# The electronic structure of CuBPbBr7, state by state

The nominal charges in CuBPbBr7 are Cu +2, B +3, Pb +2 and Br -1. A search with a learned interatomic potential found its low states, of which a few were chosen to stand for the rest. The states were relaxed in DFT (VASP 6.6.1, r²SCAN+rVV10, PAW, a cutoff of 600 eV, no spin-orbit coupling and no U), keeping their symmetry. They were picked by the potential's energies, as the lowest states of the close polymorphs and of some unlike ones, so some low states are left out. The relaxations used a coarser k-mesh than the final energies and bands. Spins started parallel, so other magnetic orders weren't tried here. A structure is given by its space group, its conventional cell in Å and degrees, and one atom of each site, with its Wyckoff position and fractional coordinates. Wave vectors and meshes refer to the primitive cell that was calculated, which isn't always the one printed. An atom's neighbours are those within 1.2 times the distance of its nearest, with each distance scaled by the two atoms' covalent radii, and any within the sum of those radii.

S1, an ordered state, has 20 atoms in the cell that was calculated.
Its relaxation, from the learned potential's structure, with the volume in Å³/atom, the pressure in GPa, the largest force in eV/Å and the energy in meV/atom above the last step's:
29.384 +0.71 0.196 +1.47
29.975 +0.58 0.190 +1.27
30.046 -0.10 0.041 +0.19
29.438 +0.07 0.035 +0.17
29.686 +0.11 0.014 0.00
29.915 +0.07 0.015 0.00
29.820 0.00 0.003 -0.02
28.993 +0.19 0.079 +0.96
29.669 +0.05 0.011 0.00
Relaxed:
P-1; a 6.965, b 9.154, c 10.152, α 96.3, β 94.2, γ 111.7
Cu 2i 0.751 0.500 0.009
B 2i 0.669 0.853 0.664
Pb 2i 0.895 0.248 0.439
Br 2i 0.594 0.686 0.077
Br 2i 0.051 0.963 0.314
Br 2i 0.873 0.520 0.332
Br 2i 0.283 0.343 0.293
Br 2i 0.487 0.909 0.787
Br 2i 0.901 0.303 0.979
Br 2i 0.459 0.194 0.532
Cu has 4 Br at 2.40–2.41 Å; B has 4 Br at 2.01–2.05 Å; Pb has 7 Br at 2.87–3.40 Å.
By those neighbours, the Cu polyhedra share edges with one another and form chains; no two B share an anion; the Pb polyhedra share edges with one another and form chains. All the bonds between cations and anions together form chains and sheets.

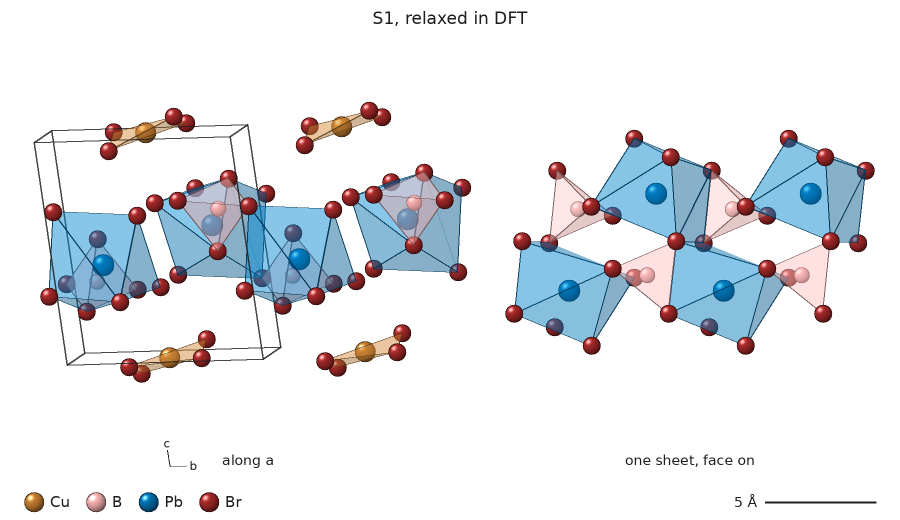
S1, relaxed in DFT, seen along a (left) and as one sheet, face on (right), with its conventional cell outlined. Polyhedra are drawn round Cu, B and Pb.

Volume 29.67 Å³/atom. Energy +0.6 meV/atom above DFT's lowest, where the learned potential had 0.0 above its own lowest of these.
On the final k-mesh, 4×3×3, the largest force is 0.009 eV/Å.
The gap is 0.60 eV, and the smallest direct one 1.41 eV.
The valence top lies at V_2 in the up spin, and is 68% Br p and 30% Cu d. Its inverse masses along x, y and z are 1.93, 0.04 and 0.07 per electron mass.
The conduction bottom lies at k = (0.500, 0.333, 0.000) in the calculated cell's axes in the down spin, and is 60% Cu d and 37% Br p. Its inverse masses along x, y and z are 1.08, 0.11 and 0.08 per electron mass.
The net moment's size is 2.00 μB for the 20 atoms, with Cu 0.46 and Br 0.00 to 0.20 in the atoms' spheres.
The relaxation and the bands in r²SCAN+rVV10 took 2365 s on 16 CPU cores (AMD EPYC).
The bands nearest the valence top, in eV from it, for the up spin:
Γ: -1.24 -1.19 -1.14 -1.05 -0.96 -0.90 -0.30 -0.01 3.17 3.75 3.82 3.95 4.10 4.37 4.46 4.60
X: -1.22 -1.20 -1.07 -1.06 -0.93 -0.92 -0.28 0.00 3.11 3.78 3.83 4.06 4.11 4.42 4.51 4.60
Y: -1.21 -1.18 -1.16 -1.10 -0.91 -0.79 -0.25 -0.01 3.59 3.64 3.89 3.90 3.97 4.21 4.46 4.49
Z: -1.25 -1.16 -1.13 -1.10 -0.97 -0.92 -0.55 -0.53 3.19 3.52 3.60 3.91 4.05 4.07 4.64 4.79
R_2: -1.19 -1.18 -1.14 -1.12 -1.06 -1.02 -0.56 -0.49 2.99 3.20 3.85 3.99 4.00 4.29 4.37 4.94
T_2: -1.25 -1.16 -1.09 -1.08 -1.02 -1.00 -0.57 -0.51 3.02 3.24 3.83 3.98 3.99 4.30 4.39 4.85
U_2: -1.21 -1.19 -1.18 -1.05 -1.01 -0.94 -0.54 -0.51 3.22 3.49 3.60 3.82 4.02 4.14 4.71 4.83
V_2: -1.18 -1.17 -1.06 -1.02 -1.01 -0.89 -0.26 0.00 3.55 3.61 3.95 3.98 3.99 4.17 4.41 4.76
0.5 of the way from Γ to X: -1.23 -1.19 -1.10 -1.07 -0.95 -0.90 -0.29 -0.01 3.13 3.77 3.83 4.01 4.11 4.39 4.46 4.61
0.5 of the way from Y to Γ: -1.22 -1.18 -1.14 -1.10 -0.94 -0.83 -0.27 -0.01 3.31 3.71 3.84 3.99 4.04 4.27 4.43 4.60
0.5 of the way from Γ to Z: -1.27 -1.19 -1.08 -1.06 -0.96 -0.92 -0.39 -0.30 3.34 3.42 3.75 3.94 4.05 4.31 4.44 4.84
0.5 of the way from R_2 to Γ: -1.19 -1.19 -1.14 -1.07 -1.02 -0.88 -0.40 -0.29 3.24 3.33 3.77 3.89 4.04 4.46 4.53 4.64
0.5 of the way from Γ to T_2: -1.24 -1.17 -1.14 -1.07 -1.01 -0.87 -0.41 -0.29 3.25 3.37 3.73 3.90 4.04 4.43 4.52 4.67
0.5 of the way from U_2 to Γ: -1.25 -1.16 -1.08 -1.03 -1.02 -0.94 -0.40 -0.29 3.33 3.38 3.78 3.94 4.02 4.34 4.50 4.78
0.5 of the way from Γ to V_2: -1.24 -1.18 -1.12 -1.07 -0.95 -0.89 -0.28 0.00 3.28 3.73 3.88 4.01 4.09 4.30 4.37 4.59
The bands nearest the valence top, in eV from it, for the down spin:
Γ: -1.25 -1.22 -1.09 -1.08 -0.98 -0.96 -0.78 -0.67 0.91 1.06 3.17 3.75 3.83 3.97 4.11 4.38
X: -1.19 -1.14 -1.12 -1.11 -0.97 -0.95 -0.75 -0.68 0.91 1.07 3.11 3.79 3.83 4.07 4.12 4.49
Y: -1.24 -1.16 -1.12 -1.05 -1.01 -0.99 -0.73 -0.60 0.94 1.06 3.59 3.64 3.90 3.91 3.98 4.23
Z: -1.34 -1.31 -1.13 -1.09 -0.95 -0.90 -0.84 -0.80 0.62 0.64 3.19 3.52 3.61 3.92 4.05 4.08
R_2: -1.29 -1.18 -1.11 -1.08 -0.94 -0.93 -0.91 -0.87 0.62 0.65 3.00 3.20 3.85 3.99 4.01 4.30
T_2: -1.28 -1.19 -1.12 -1.08 -0.93 -0.89 -0.88 -0.87 0.61 0.64 3.02 3.25 3.84 3.98 4.00 4.30
U_2: -1.34 -1.18 -1.15 -1.11 -0.95 -0.90 -0.85 -0.81 0.63 0.64 3.23 3.49 3.60 3.82 4.02 4.15
V_2: -1.20 -1.17 -1.05 -1.04 -1.03 -0.98 -0.81 -0.66 0.94 1.08 3.55 3.61 3.95 3.99 4.00 4.19
0.5 of the way from Γ to X: -1.23 -1.19 -1.10 -1.09 -0.98 -0.95 -0.76 -0.68 0.91 1.07 3.14 3.77 3.84 4.03 4.12 4.42
0.5 of the way from Y to Γ: -1.23 -1.22 -1.09 -1.06 -1.01 -0.97 -0.76 -0.63 0.93 1.06 3.32 3.71 3.85 4.00 4.05 4.29
0.5 of the way from Γ to Z: -1.31 -1.26 -1.15 -1.08 -1.00 -0.90 -0.80 -0.72 0.79 0.83 3.34 3.42 3.75 3.95 4.06 4.31
0.5 of the way from R_2 to Γ: -1.26 -1.21 -1.13 -1.06 -0.99 -0.94 -0.82 -0.70 0.78 0.83 3.24 3.34 3.77 3.89 4.05 4.47
0.5 of the way from Γ to T_2: -1.29 -1.24 -1.19 -1.06 -1.02 -0.93 -0.81 -0.70 0.78 0.83 3.25 3.37 3.74 3.91 4.06 4.44
0.5 of the way from U_2 to Γ: -1.31 -1.22 -1.16 -1.05 -0.99 -0.89 -0.82 -0.73 0.79 0.83 3.34 3.38 3.79 3.95 4.03 4.35
0.5 of the way from Γ to V_2: -1.25 -1.20 -1.11 -1.09 -1.01 -0.97 -0.77 -0.66 0.92 1.07 3.28 3.73 3.88 4.01 4.10 4.31
The density of states per eV and atom, smeared by 0.1 eV, against the energy in eV from the valence top. An orbital's share counts only what lies in the atoms' spheres. Energies with no states are left out. Columns: total, B s, B p, Cu d, Br s, Br p, Br d, Pb s, Pb p, up, down.
-8.0: 0.38 0.02 0.00 0.00 0.01 0.04 0.00 0.18 0.00 0.19 0.19
-7.8: 0.34 0.02 0.00 0.00 0.02 0.05 0.00 0.14 0.00 0.17 0.17
-7.6: 0.33 0.05 0.00 0.00 0.03 0.07 0.00 0.07 0.00 0.16 0.16
-7.4: 0.61 0.11 0.00 0.00 0.07 0.16 0.01 0.07 0.00 0.31 0.31
-7.2: 0.17 0.02 0.00 0.00 0.02 0.04 0.00 0.03 0.00 0.09 0.09
-5.4: 0.04 0.00 0.00 0.00 0.00 0.02 0.00 0.00 0.00 0.03 0.01
-5.2: 0.25 0.00 0.02 0.01 0.00 0.10 0.00 0.00 0.00 0.13 0.11
-5.0: 1.07 0.00 0.10 0.02 0.02 0.45 0.01 0.00 0.01 0.56 0.51
-4.8: 1.40 0.00 0.13 0.05 0.02 0.59 0.01 0.01 0.01 0.73 0.66
-4.6: 1.08 0.00 0.08 0.18 0.02 0.41 0.01 0.00 0.00 0.62 0.45
-4.4: 0.48 0.00 0.02 0.13 0.01 0.16 0.00 0.00 0.00 0.33 0.15
-4.2: 0.18 0.00 0.00 0.05 0.00 0.06 0.00 0.00 0.00 0.08 0.10
-4.0: 0.19 0.00 0.00 0.04 0.00 0.07 0.00 0.00 0.00 0.17 0.02
-3.8: 0.42 0.00 0.00 0.07 0.00 0.17 0.00 0.00 0.00 0.17 0.24
-3.6: 0.73 0.00 0.00 0.08 0.00 0.32 0.00 0.00 0.02 0.29 0.44
-3.4: 0.96 0.00 0.01 0.12 0.00 0.41 0.00 0.00 0.02 0.48 0.48
-3.2: 1.06 0.00 0.01 0.20 0.00 0.43 0.00 0.00 0.02 0.54 0.53
-3.0: 1.12 0.00 0.01 0.22 0.00 0.45 0.00 0.00 0.02 0.55 0.57
-2.8: 1.09 0.00 0.01 0.26 0.00 0.43 0.00 0.00 0.02 0.54 0.55
-2.6: 1.31 0.00 0.01 0.42 0.00 0.47 0.00 0.00 0.01 0.73 0.58
-2.4: 1.43 0.00 0.01 0.52 0.00 0.49 0.00 0.00 0.01 0.73 0.70
-2.2: 1.28 0.00 0.00 0.46 0.00 0.45 0.00 0.00 0.01 0.61 0.67
-2.0: 1.41 0.00 0.01 0.33 0.00 0.63 0.00 0.01 0.01 0.71 0.70
-1.8: 1.68 0.00 0.00 0.27 0.00 0.85 0.00 0.01 0.01 0.80 0.88
-1.6: 1.62 0.00 0.00 0.21 0.00 0.86 0.00 0.02 0.01 0.80 0.82
-1.4: 1.59 0.00 0.00 0.19 0.00 0.88 0.00 0.02 0.01 0.78 0.81
-1.2: 1.59 0.00 0.00 0.18 0.00 0.88 0.00 0.04 0.01 0.82 0.77
-1.0: 1.31 0.00 0.00 0.21 0.00 0.69 0.00 0.04 0.01 0.63 0.67
-0.8: 0.60 0.00 0.00 0.15 0.00 0.29 0.00 0.01 0.00 0.16 0.44
-0.6: 0.22 0.00 0.00 0.06 0.00 0.10 0.00 0.00 0.00 0.09 0.13
-0.4: 0.22 0.00 0.00 0.06 0.00 0.11 0.00 0.00 0.00 0.22 0.00
-0.2: 0.13 0.00 0.00 0.03 0.00 0.07 0.00 0.00 0.00 0.13 0.00
0.0: 0.05 0.00 0.00 0.01 0.00 0.03 0.00 0.00 0.00 0.05 0.00
0.2: 0.01 0.00 0.00 0.00 0.00 0.00 0.00 0.00 0.00 0.01 0.00
0.4: 0.01 0.00 0.00 0.00 0.00 0.00 0.00 0.00 0.00 0.00 0.01
0.6: 0.12 0.00 0.00 0.06 0.00 0.04 0.00 0.00 0.00 0.00 0.12
0.8: 0.24 0.00 0.00 0.12 0.00 0.08 0.00 0.00 0.00 0.00 0.24
1.0: 0.11 0.00 0.00 0.05 0.00 0.04 0.00 0.00 0.00 0.00 0.11
1.2: 0.02 0.00 0.00 0.01 0.00 0.01 0.00 0.00 0.00 0.00 0.02
3.0: 0.08 0.00 0.00 0.00 0.00 0.01 0.00 0.00 0.02 0.04 0.04
3.2: 0.28 0.01 0.00 0.00 0.01 0.03 0.01 0.00 0.08 0.14 0.14
3.4: 0.42 0.01 0.01 0.00 0.01 0.05 0.01 0.00 0.13 0.21 0.21
3.6: 0.28 0.01 0.00 0.00 0.01 0.04 0.01 0.00 0.09 0.14 0.14
3.8: 0.58 0.01 0.01 0.00 0.01 0.08 0.02 0.00 0.18 0.29 0.28
4.0: 0.77 0.01 0.01 0.00 0.02 0.12 0.03 0.00 0.23 0.39 0.39
4.2: 0.40 0.02 0.01 0.00 0.01 0.07 0.02 0.00 0.10 0.20 0.20
4.4: 0.40 0.04 0.00 0.00 0.01 0.07 0.02 0.00 0.06 0.20 0.19
4.6: 0.41 0.05 0.00 0.00 0.02 0.08 0.02 0.00 0.04 0.20 0.20
4.8: 0.36 0.05 0.01 0.00 0.02 0.07 0.03 0.00 0.02 0.18 0.18
5.0: 0.24 0.02 0.01 0.00 0.01 0.04 0.02 0.00 0.01 0.13 0.11
5.2: 0.37 0.01 0.04 0.00 0.02 0.05 0.03 0.00 0.01 0.18 0.19
5.4: 0.65 0.01 0.10 0.00 0.03 0.08 0.05 0.00 0.01 0.33 0.31
5.6: 0.75 0.01 0.12 0.00 0.03 0.10 0.07 0.00 0.01 0.38 0.38
5.8: 0.77 0.00 0.14 0.00 0.02 0.11 0.07 0.00 0.02 0.37 0.40
6.0: 0.56 0.00 0.11 0.00 0.02 0.09 0.05 0.00 0.02 0.28 0.28
6.2: 0.51 0.00 0.09 0.00 0.01 0.09 0.05 0.00 0.02 0.26 0.26
6.4: 0.19 0.00 0.03 0.00 0.00 0.04 0.02 0.00 0.01 0.07 0.11
6.6: 0.31 0.00 0.02 0.00 0.00 0.04 0.03 0.00 0.00 0.16 0.15
6.8: 0.45 0.00 0.02 0.00 0.01 0.05 0.03 0.00 0.00 0.23 0.22
7.0: 0.40 0.00 0.01 0.00 0.01 0.05 0.03 0.00 0.00 0.20 0.19
7.2: 0.31 0.00 0.01 0.00 0.01 0.03 0.02 0.00 0.00 0.15 0.16
7.4: 0.21 0.00 0.00 0.00 0.01 0.02 0.01 0.00 0.00 0.11 0.10
7.6: 0.38 0.00 0.01 0.00 0.01 0.03 0.03 0.00 0.00 0.20 0.18
7.8: 0.60 0.00 0.01 0.00 0.02 0.05 0.05 0.00 0.01 0.30 0.29

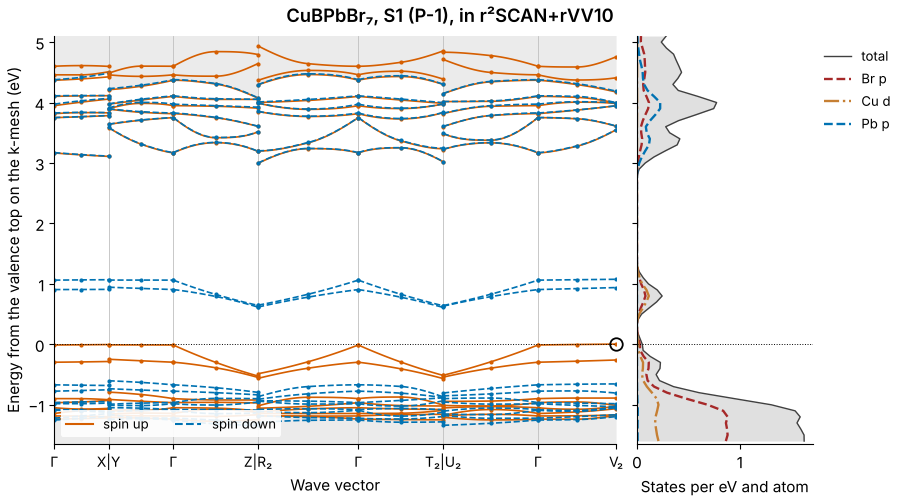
Bands and density of states of S1, in its cell of 20 atoms. The gap is 0.60 eV and indirect. The valence top lies at V₂ with most weight on Br p, and the conduction bottom at k = (0.50, 0.33, 0.00) in the calculated cell's axes with most on Cu d. Dots are calculated levels and lines join them in order of energy; only 16 bands round the valence top were kept for each spin, and any others lie in the grey areas. A ring marks the valence top.

S11, an ordered state, has 20 atoms in the cell that was calculated.
Its relaxation, from the learned potential's structure, with the volume in Å³/atom, the pressure in GPa, the largest force in eV/Å and the energy in meV/atom above the last step's:
30.084 +0.57 0.202 +1.27
30.689 +0.35 0.204 +1.22
30.321 +0.03 0.026 +0.08
30.256 +0.02 0.025 +0.03
30.298 +0.01 0.010 0.00
Relaxed:
P1; a 4.210, b 6.123, c 23.704, α 93.7, β 90.0, γ 96.3
Cu 0.604 0.667 0.509
Cu 0.111 0.165 0.509
B 0.454 0.966 0.271
B 0.257 0.864 0.747
Pb 0.568 0.196 0.074
Pb 0.140 0.635 0.942
Br 0.147 0.999 0.818
Br 0.108 0.567 0.725
Br 0.518 0.035 0.697
Br 0.623 0.506 0.865
Br 0.517 0.370 0.571
Br 0.601 0.263 0.292
Br 0.563 0.831 0.200
Br 0.194 0.795 0.321
Br 0.648 0.663 0.045
Br 0.060 0.169 0.972
Br 0.694 0.967 0.448
Br 0.022 0.864 0.570
Br 0.199 0.462 0.447
Br 0.084 0.325 0.152
Cu has 4 Br at 2.41–2.44 Å; B has 3 Br at 1.89–1.91 Å; Pb has 6 Br at 2.85–3.35 Å.
By those neighbours, the Cu polyhedra share edges with one another and form chains; no two B share an anion; the Pb polyhedra share corners and edges with one another and form sheets. All the bonds between cations and anions together form isolated groups, chains and sheets.

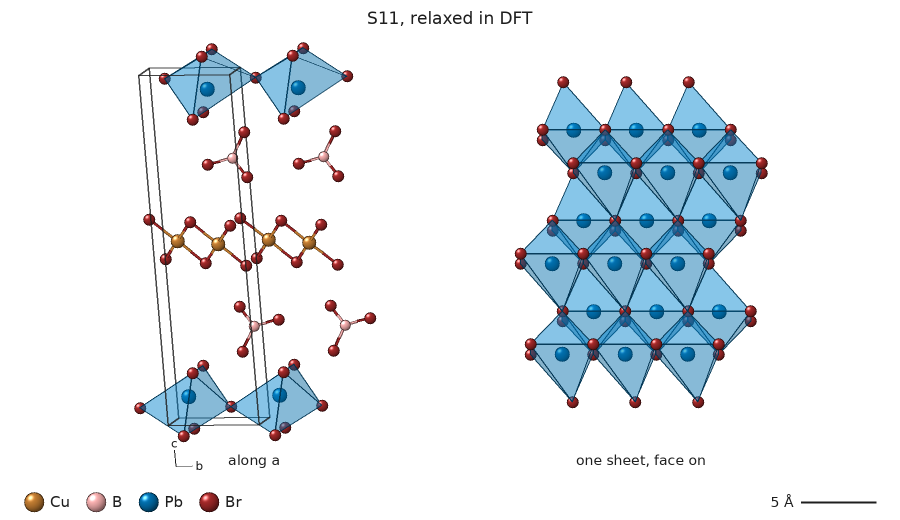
S11, relaxed in DFT, seen along a (left) and as one sheet, face on (right), with its conventional cell outlined. Polyhedra are drawn round Pb.

Volume 30.30 Å³/atom. Energy +1.7 meV/atom above DFT's lowest, where the learned potential had +2.2 above its own lowest of these.
On the final k-mesh, 6×4×1, the largest force is 0.031 eV/Å.
The gap is 0.45 eV, and the smallest direct one 1.01 eV.
The valence top lies at k = (0.000, 0.000, 0.000) in the calculated cell's axes in the up spin, and is 69% Br p and 31% Cu d. Its inverse masses along x, y and z are 0.81, 2.28 and 0.00 per electron mass.
The conduction bottom lies at Z in the down spin, and is 61% Cu d and 36% Br p. Its inverse masses along x, y and z are 0.02, 0.68 and 0.00 per electron mass.
The net moment's size is 2.00 μB for the 20 atoms, with Cu 0.46 and Br 0.00 to 0.21 in the atoms' spheres.
The relaxation and the bands in r²SCAN+rVV10 took 3097 s on 16 CPU cores (AMD EPYC).
The bands nearest the valence top, in eV from it, for the up spin:
Γ: -1.07 -1.00 -0.89 -0.81 -0.68 -0.50 -0.39 0.00 3.12 3.28 3.46 3.65 4.15 4.31 4.40 4.70
X: -1.40 -1.35 -1.16 -1.14 -1.06 -0.97 -0.71 -0.70 3.54 3.58 3.95 4.02 4.46 4.57 5.11 5.25
Y: -1.07 -1.02 -0.86 -0.82 -0.69 -0.48 -0.40 0.00 3.12 3.29 3.44 3.66 4.16 4.36 4.38 4.71
Z: -1.11 -1.11 -1.01 -0.98 -0.72 -0.66 -0.62 -0.55 2.65 2.88 3.21 3.39 3.70 4.02 4.64 4.83
R_2: -1.06 -0.97 -0.89 -0.84 -0.73 -0.65 -0.36 -0.05 2.80 3.04 3.55 3.58 4.03 4.04 4.63 4.71
T_2: -1.14 -1.09 -1.01 -0.97 -0.72 -0.65 -0.64 -0.55 2.65 2.88 3.22 3.39 3.70 4.02 4.64 4.83
U_2: -1.08 -0.96 -0.93 -0.77 -0.77 -0.65 -0.36 -0.05 2.80 3.04 3.56 3.57 4.03 4.03 4.62 4.73
V_2: -1.34 -1.31 -1.23 -1.11 -1.07 -0.97 -0.71 -0.70 3.53 3.60 3.95 4.01 4.46 4.57 5.11 5.26
0.5 of the way from Γ to X: -1.16 -1.12 -1.02 -0.98 -0.84 -0.72 -0.55 -0.43 3.44 3.52 3.92 4.22 4.28 4.55 4.83 5.03
0.5 of the way from Y to Γ: -1.07 -1.01 -0.88 -0.82 -0.69 -0.49 -0.40 0.00 3.12 3.29 3.46 3.65 4.15 4.33 4.39 4.71
0.5 of the way from Γ to Z: -1.07 -1.00 -0.96 -0.87 -0.70 -0.57 -0.50 -0.43 2.81 3.18 3.33 3.55 4.17 4.31 4.68 4.76
0.5 of the way from R_2 to Γ: -1.12 -1.07 -1.03 -0.87 -0.68 -0.60 -0.38 -0.03 3.31 3.46 3.65 3.91 4.06 4.21 4.76 4.83
0.5 of the way from Γ to T_2: -1.11 -1.02 -0.93 -0.88 -0.70 -0.57 -0.50 -0.43 2.81 3.18 3.33 3.55 4.17 4.31 4.67 4.76
0.5 of the way from U_2 to Γ: -1.13 -1.06 -1.03 -0.86 -0.69 -0.60 -0.38 -0.03 3.32 3.45 3.66 3.91 4.06 4.21 4.76 4.83
0.5 of the way from Γ to V_2: -1.16 -1.10 -1.03 -0.97 -0.84 -0.72 -0.55 -0.43 3.44 3.51 3.92 4.22 4.28 4.55 4.83 5.01
The bands nearest the valence top, in eV from it, for the down spin:
Γ: -1.13 -1.11 -1.05 -0.88 -0.68 -0.68 -0.50 -0.47 0.78 1.10 3.13 3.29 3.47 3.65 4.15 4.42
X: -1.53 -1.39 -1.33 -1.32 -1.12 -0.98 -0.83 -0.79 0.46 0.46 3.54 3.59 3.95 4.02 4.46 4.57
Y: -1.12 -1.11 -1.06 -0.85 -0.73 -0.63 -0.50 -0.48 0.78 1.10 3.12 3.30 3.45 3.66 4.16 4.47
Z: -1.14 -1.07 -0.94 -0.94 -0.84 -0.78 -0.64 -0.55 0.45 0.48 2.65 2.88 3.22 3.40 3.70 4.02
R_2: -1.17 -1.14 -0.96 -0.88 -0.78 -0.74 -0.65 -0.48 0.83 1.05 2.80 3.04 3.55 3.58 4.03 4.04
T_2: -1.14 -1.07 -0.94 -0.94 -0.84 -0.78 -0.64 -0.55 0.45 0.48 2.65 2.88 3.22 3.39 3.70 4.02
U_2: -1.17 -1.13 -0.97 -0.91 -0.77 -0.72 -0.65 -0.48 0.83 1.05 2.80 3.04 3.56 3.57 4.03 4.04
V_2: -1.55 -1.39 -1.33 -1.28 -1.13 -0.98 -0.83 -0.79 0.46 0.46 3.53 3.60 3.95 4.02 4.46 4.57
0.5 of the way from Γ to X: -1.17 -1.07 -1.05 -0.99 -0.91 -0.87 -0.79 -0.71 0.64 0.71 3.44 3.52 3.92 4.22 4.28 4.55
0.5 of the way from Y to Γ: -1.12 -1.10 -1.06 -0.86 -0.71 -0.64 -0.50 -0.47 0.78 1.10 3.13 3.29 3.46 3.66 4.16 4.45
0.5 of the way from Γ to Z: -1.16 -1.10 -1.00 -0.89 -0.71 -0.69 -0.63 -0.54 0.66 0.72 2.81 3.19 3.33 3.55 4.17 4.31
0.5 of the way from R_2 to Γ: -1.16 -1.04 -1.00 -0.97 -0.89 -0.81 -0.67 -0.59 0.81 1.07 3.32 3.47 3.65 3.91 4.06 4.21
0.5 of the way from Γ to T_2: -1.13 -1.10 -1.03 -0.87 -0.74 -0.67 -0.63 -0.55 0.66 0.72 2.81 3.19 3.33 3.55 4.17 4.31
0.5 of the way from U_2 to Γ: -1.15 -1.05 -1.01 -0.94 -0.90 -0.82 -0.67 -0.59 0.81 1.07 3.32 3.46 3.66 3.91 4.06 4.21
0.5 of the way from Γ to V_2: -1.21 -1.07 -1.03 -1.01 -0.91 -0.84 -0.83 -0.71 0.64 0.71 3.45 3.52 3.92 4.22 4.28 4.55
The density of states per eV and atom, smeared by 0.1 eV, against the energy in eV from the valence top. An orbital's share counts only what lies in the atoms' spheres. Energies with no states are left out. Columns: total, B s, B p, Cu d, Br s, Br p, Br d, Pb s, Pb p, up, down.
-8.0: 0.02 0.00 0.00 0.00 0.00 0.00 0.00 0.01 0.00 0.01 0.01
-7.8: 0.24 0.00 0.00 0.00 0.01 0.02 0.00 0.14 0.00 0.12 0.12
-7.6: 0.41 0.00 0.00 0.00 0.01 0.03 0.00 0.23 0.00 0.20 0.20
-7.4: 0.22 0.00 0.00 0.00 0.01 0.02 0.00 0.12 0.00 0.11 0.11
-7.2: 0.50 0.09 0.00 0.00 0.05 0.14 0.01 0.05 0.00 0.25 0.25
-7.0: 0.57 0.12 0.00 0.00 0.07 0.18 0.01 0.03 0.00 0.28 0.29
-6.8: 0.04 0.01 0.00 0.00 0.00 0.01 0.00 0.00 0.00 0.02 0.02
-5.6: 0.01 0.00 0.00 0.00 0.00 0.00 0.00 0.00 0.00 0.01 0.00
-5.4: 0.08 0.00 0.00 0.01 0.00 0.03 0.00 0.00 0.00 0.06 0.02
-5.2: 0.16 0.00 0.00 0.02 0.00 0.06 0.00 0.00 0.00 0.08 0.07
-5.0: 0.44 0.00 0.03 0.04 0.01 0.18 0.00 0.00 0.00 0.27 0.16
-4.8: 1.28 0.00 0.14 0.12 0.02 0.54 0.01 0.00 0.00 0.68 0.60
-4.6: 1.20 0.00 0.12 0.17 0.03 0.49 0.01 0.00 0.00 0.71 0.49
-4.4: 0.33 0.00 0.02 0.06 0.01 0.13 0.00 0.00 0.00 0.18 0.15
-4.2: 0.22 0.00 0.01 0.04 0.00 0.08 0.00 0.00 0.00 0.15 0.07
-4.0: 0.52 0.00 0.01 0.05 0.00 0.21 0.00 0.00 0.00 0.24 0.28
-3.8: 0.60 0.00 0.02 0.06 0.00 0.24 0.00 0.00 0.00 0.29 0.31
-3.6: 0.67 0.00 0.01 0.11 0.00 0.26 0.00 0.00 0.01 0.32 0.34
-3.4: 0.96 0.00 0.01 0.17 0.00 0.37 0.00 0.00 0.02 0.44 0.52
-3.2: 0.92 0.00 0.01 0.22 0.00 0.33 0.00 0.00 0.02 0.47 0.45
-3.0: 0.87 0.00 0.01 0.20 0.00 0.32 0.00 0.00 0.02 0.41 0.46
-2.8: 1.04 0.00 0.01 0.30 0.00 0.36 0.00 0.00 0.03 0.52 0.52
-2.6: 1.20 0.00 0.00 0.43 0.00 0.39 0.00 0.00 0.02 0.62 0.58
-2.4: 1.46 0.00 0.00 0.51 0.00 0.50 0.00 0.00 0.01 0.87 0.60
-2.2: 1.60 0.00 0.01 0.45 0.00 0.63 0.00 0.00 0.01 0.82 0.79
-2.0: 1.72 0.00 0.01 0.36 0.00 0.78 0.00 0.01 0.01 0.78 0.94
-1.8: 2.02 0.00 0.01 0.31 0.00 1.01 0.00 0.01 0.01 0.92 1.09
-1.6: 1.64 0.00 0.00 0.18 0.00 0.90 0.00 0.01 0.01 0.77 0.87
-1.4: 1.05 0.00 0.00 0.11 0.00 0.58 0.00 0.01 0.00 0.50 0.55
-1.2: 1.25 0.00 0.00 0.13 0.00 0.70 0.00 0.01 0.00 0.66 0.58
-1.0: 1.23 0.00 0.00 0.13 0.00 0.69 0.00 0.03 0.01 0.64 0.59
-0.8: 0.95 0.00 0.00 0.16 0.00 0.50 0.00 0.03 0.00 0.40 0.55
-0.6: 0.75 0.00 0.00 0.11 0.00 0.40 0.00 0.04 0.00 0.39 0.35
-0.4: 0.26 0.00 0.00 0.05 0.00 0.14 0.00 0.01 0.00 0.19 0.06
-0.2: 0.07 0.00 0.00 0.02 0.00 0.04 0.00 0.00 0.00 0.06 0.00
0.0: 0.04 0.00 0.00 0.01 0.00 0.02 0.00 0.00 0.00 0.04 0.00
0.4: 0.08 0.00 0.00 0.04 0.00 0.03 0.00 0.00 0.00 0.00 0.08
0.6: 0.18 0.00 0.00 0.09 0.00 0.06 0.00 0.00 0.00 0.00 0.18
0.8: 0.15 0.00 0.00 0.07 0.00 0.05 0.00 0.00 0.00 0.00 0.15
1.0: 0.07 0.00 0.00 0.03 0.00 0.03 0.00 0.00 0.00 0.00 0.07
1.2: 0.02 0.00 0.00 0.01 0.00 0.01 0.00 0.00 0.00 0.00 0.02
2.6: 0.05 0.00 0.00 0.00 0.00 0.00 0.00 0.00 0.01 0.02 0.02
2.8: 0.13 0.00 0.00 0.00 0.00 0.01 0.00 0.00 0.04 0.07 0.07
3.0: 0.16 0.00 0.01 0.00 0.01 0.02 0.00 0.00 0.04 0.08 0.08
3.2: 0.25 0.00 0.03 0.00 0.01 0.03 0.01 0.00 0.04 0.13 0.12
3.4: 0.44 0.00 0.10 0.00 0.00 0.07 0.02 0.00 0.03 0.22 0.22
3.6: 0.52 0.00 0.12 0.00 0.01 0.08 0.03 0.00 0.04 0.26 0.26
3.8: 0.22 0.00 0.02 0.00 0.00 0.03 0.01 0.00 0.05 0.11 0.11
4.0: 0.53 0.00 0.02 0.00 0.01 0.09 0.01 0.00 0.15 0.26 0.26
4.2: 0.41 0.00 0.01 0.00 0.01 0.06 0.01 0.00 0.13 0.21 0.20
4.4: 0.28 0.00 0.00 0.00 0.01 0.04 0.01 0.00 0.09 0.14 0.14
4.6: 0.34 0.00 0.00 0.00 0.00 0.05 0.01 0.00 0.11 0.18 0.16
4.8: 0.42 0.01 0.00 0.00 0.01 0.06 0.02 0.00 0.10 0.24 0.19
5.0: 0.48 0.01 0.00 0.00 0.01 0.08 0.02 0.00 0.09 0.22 0.26
5.2: 0.50 0.04 0.00 0.00 0.02 0.09 0.03 0.00 0.07 0.26 0.24
5.4: 0.50 0.05 0.00 0.00 0.02 0.10 0.04 0.00 0.02 0.26 0.24
5.6: 0.46 0.05 0.00 0.00 0.02 0.09 0.04 0.00 0.00 0.22 0.24
5.8: 0.33 0.02 0.00 0.00 0.01 0.06 0.02 0.00 0.00 0.16 0.16
6.0: 0.21 0.00 0.00 0.00 0.01 0.03 0.01 0.00 0.00 0.08 0.13
6.2: 0.16 0.00 0.00 0.00 0.01 0.01 0.01 0.00 0.00 0.08 0.09
6.4: 0.22 0.00 0.01 0.00 0.01 0.02 0.02 0.00 0.00 0.12 0.11
6.6: 0.55 0.01 0.05 0.00 0.02 0.04 0.05 0.00 0.00 0.28 0.27
6.8: 0.65 0.01 0.07 0.00 0.03 0.06 0.07 0.00 0.01 0.32 0.33
7.0: 0.52 0.00 0.05 0.00 0.02 0.05 0.05 0.00 0.01 0.26 0.26
7.2: 0.42 0.00 0.03 0.00 0.01 0.04 0.04 0.00 0.00 0.21 0.21
7.4: 0.56 0.00 0.07 0.00 0.02 0.06 0.07 0.00 0.01 0.28 0.28
7.6: 0.62 0.00 0.06 0.00 0.02 0.06 0.07 0.00 0.01 0.31 0.31

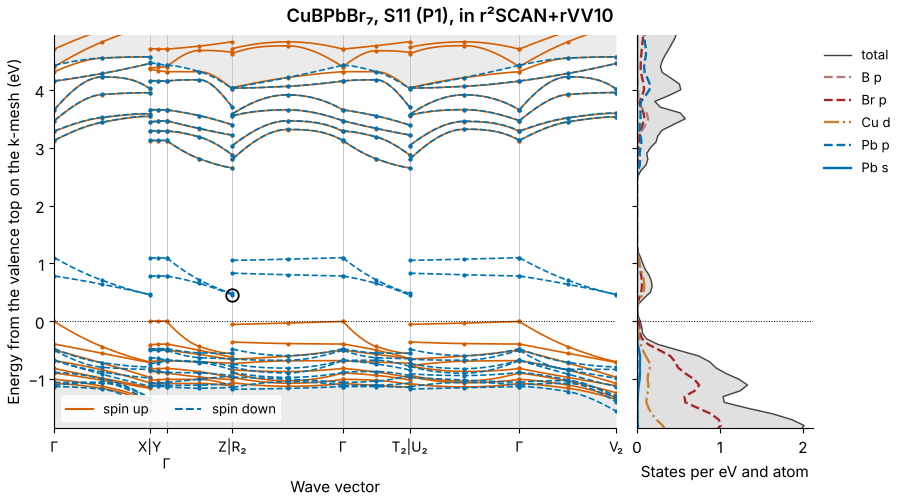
Bands and density of states of S11, in its cell of 20 atoms. The gap is 0.45 eV and indirect. The valence top lies at Γ with most weight on Br p, and the conduction bottom at Z with most on Cu d. Dots are calculated levels and lines join them in order of energy; only 16 bands round the valence top were kept for each spin, and any others lie in the grey areas. A ring marks the conduction bottom.

S13, an ordered state, has 20 atoms in the cell that was calculated.
Its relaxation, from the learned potential's structure, with the volume in Å³/atom, the pressure in GPa, the largest force in eV/Å and the energy in meV/atom above the last step's:
30.112 +0.56 0.200 +1.22
30.718 +0.35 0.201 +1.18
30.342 +0.04 0.026 +0.06
30.316 +0.01 0.012 0.00
Relaxed:
P1; a 4.203, b 6.122, c 23.819, α 93.1, β 94.2, γ 96.3
Cu 0.053 0.008 0.504
Cu 0.553 0.508 0.504
B 0.588 0.086 0.265
B 0.518 0.924 0.742
Pb 0.373 0.759 0.069
Pb 0.735 0.251 0.938
Br 0.664 0.823 0.812
Br 0.655 0.211 0.721
Br 0.232 0.729 0.691
Br 0.213 0.339 0.861
Br 0.173 0.336 0.566
Br 0.451 0.799 0.286
Br 0.443 0.187 0.195
Br 0.873 0.282 0.316
Br 0.279 0.277 0.041
Br 0.830 0.733 0.966
Br 0.933 0.680 0.442
Br 0.669 0.838 0.565
Br 0.436 0.178 0.443
Br 0.896 0.671 0.146
Cu has 4 Br at 2.40–2.45 Å; B has 3 Br at 1.89–1.91 Å; Pb has 6 Br at 2.85–3.34 Å.
By those neighbours, the Cu polyhedra share edges with one another and form chains; no two B share an anion; the Pb polyhedra share corners and edges with one another and form sheets. All the bonds between cations and anions together form isolated groups, chains and sheets.

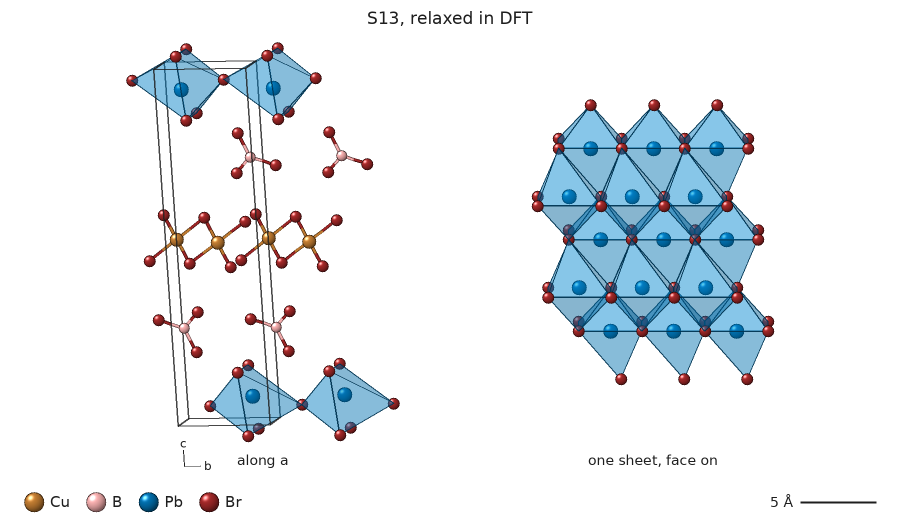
S13, relaxed in DFT, seen along a (left) and as one sheet, face on (right), with its conventional cell outlined. Polyhedra are drawn round Pb.

Volume 30.32 Å³/atom. Energy +1.9 meV/atom above DFT's lowest, where the learned potential had +2.3 above its own lowest of these.
On the final k-mesh, 6×4×1, the largest force is 0.035 eV/Å.
The gap is 0.41 eV, and the smallest direct one 0.98 eV.
The valence top lies at k = (0.000, 0.000, 0.000) in the calculated cell's axes in the up spin, and is 69% Br p and 31% Cu d. Its inverse masses along x, y and z are 0.82, 2.30 and 0.00 per electron mass.
The conduction bottom lies at Z in the down spin, and is 62% Cu d and 36% Br p. Its inverse masses along x, y and z are 0.32, 0.92 and 0.01 per electron mass.
The net moment's size is 2.00 μB for the 20 atoms, with Cu 0.46 and Br 0.00 to 0.20 in the atoms' spheres.
The relaxation and the bands in r²SCAN+rVV10 took 2414 s on 16 CPU cores (Intel(R) Xeon(R) Processor).
The bands nearest the valence top, in eV from it, for the up spin:
Γ: -1.07 -1.03 -0.90 -0.81 -0.71 -0.49 -0.41 0.00 3.12 3.29 3.46 3.65 4.18 4.32 4.37 4.70
X: -1.10 -1.00 -0.87 -0.82 -0.69 -0.51 -0.40 0.00 3.12 3.29 3.44 3.65 4.17 4.35 4.41 4.71
Y: -1.19 -1.10 -0.99 -0.98 -0.75 -0.66 -0.63 -0.56 2.62 2.85 3.22 3.38 3.68 4.00 4.63 4.82
Z: -1.39 -1.36 -1.18 -1.15 -1.09 -0.98 -0.80 -0.64 3.53 3.59 3.93 3.99 4.45 4.56 5.07 5.26
R_2: -1.07 -0.97 -0.94 -0.77 -0.77 -0.66 -0.36 -0.06 2.77 3.01 3.54 3.59 4.00 4.00 4.60 4.69
T_2: -1.09 -0.97 -0.89 -0.85 -0.73 -0.66 -0.36 -0.06 2.77 3.01 3.56 3.57 4.00 4.00 4.60 4.68
U_2: -1.37 -1.34 -1.21 -1.10 -1.08 -1.00 -0.80 -0.64 3.54 3.58 3.93 3.99 4.45 4.56 5.07 5.26
V_2: -1.14 -1.12 -0.99 -0.97 -0.75 -0.66 -0.63 -0.56 2.62 2.85 3.22 3.38 3.68 4.00 4.63 4.82
0.5 of the way from Γ to X: -1.09 -1.01 -0.89 -0.81 -0.70 -0.50 -0.40 0.00 3.12 3.29 3.45 3.65 4.17 4.34 4.39 4.71
0.5 of the way from Y to Γ: -1.06 -1.04 -0.95 -0.88 -0.72 -0.56 -0.53 -0.43 2.81 3.18 3.33 3.53 4.17 4.30 4.68 4.75
0.5 of the way from Γ to Z: -1.17 -1.13 -1.04 -0.98 -0.85 -0.73 -0.57 -0.43 3.44 3.52 3.91 4.20 4.29 4.53 4.83 5.04
0.5 of the way from R_2 to Γ: -1.16 -1.06 -1.04 -0.88 -0.70 -0.62 -0.39 -0.03 3.32 3.47 3.65 3.89 4.04 4.20 4.75 4.82
0.5 of the way from Γ to T_2: -1.15 -1.07 -1.04 -0.88 -0.69 -0.62 -0.39 -0.03 3.32 3.45 3.65 3.89 4.04 4.20 4.75 4.82
0.5 of the way from U_2 to Γ: -1.15 -1.11 -1.05 -0.98 -0.85 -0.73 -0.57 -0.43 3.44 3.52 3.91 4.20 4.28 4.53 4.83 5.01
0.5 of the way from Γ to V_2: -1.08 -1.02 -0.97 -0.87 -0.72 -0.57 -0.52 -0.43 2.81 3.18 3.33 3.54 4.17 4.30 4.67 4.76
The bands nearest the valence top, in eV from it, for the down spin:
Γ: -1.11 -1.08 -1.07 -0.90 -0.74 -0.63 -0.50 -0.49 0.78 1.10 3.12 3.29 3.46 3.65 4.18 4.44
X: -1.13 -1.11 -1.09 -0.86 -0.69 -0.68 -0.50 -0.49 0.78 1.10 3.13 3.30 3.45 3.65 4.17 4.48
Y: -1.12 -1.07 -0.98 -0.90 -0.83 -0.79 -0.66 -0.56 0.43 0.50 2.62 2.85 3.22 3.38 3.68 4.00
Z: -1.56 -1.38 -1.34 -1.32 -1.14 -1.01 -0.83 -0.79 0.41 0.50 3.53 3.60 3.93 3.99 4.45 4.56
R_2: -1.20 -1.13 -0.97 -0.92 -0.77 -0.74 -0.67 -0.47 0.83 1.05 2.77 3.01 3.55 3.59 4.00 4.00
T_2: -1.17 -1.16 -0.98 -0.88 -0.80 -0.73 -0.66 -0.47 0.83 1.05 2.77 3.01 3.57 3.57 4.00 4.00
U_2: -1.54 -1.42 -1.34 -1.29 -1.16 -0.99 -0.83 -0.79 0.41 0.50 3.54 3.59 3.93 4.00 4.45 4.56
V_2: -1.12 -1.07 -0.98 -0.90 -0.82 -0.80 -0.66 -0.56 0.43 0.50 2.62 2.85 3.22 3.38 3.68 4.00
0.5 of the way from Γ to X: -1.11 -1.10 -1.08 -0.88 -0.72 -0.65 -0.50 -0.49 0.78 1.10 3.12 3.30 3.46 3.65 4.17 4.46
0.5 of the way from Y to Γ: -1.15 -1.10 -1.00 -0.90 -0.75 -0.68 -0.62 -0.56 0.65 0.72 2.81 3.19 3.33 3.54 4.17 4.30
0.5 of the way from Γ to Z: -1.17 -1.07 -1.04 -1.03 -0.90 -0.89 -0.80 -0.73 0.63 0.71 3.45 3.52 3.91 4.20 4.29 4.53
0.5 of the way from R_2 to Γ: -1.16 -1.07 -1.04 -0.92 -0.89 -0.86 -0.67 -0.61 0.80 1.07 3.32 3.47 3.65 3.89 4.04 4.20
0.5 of the way from Γ to T_2: -1.18 -1.05 -1.03 -0.94 -0.90 -0.83 -0.67 -0.61 0.80 1.07 3.33 3.46 3.65 3.89 4.04 4.20
0.5 of the way from U_2 to Γ: -1.20 -1.07 -1.06 -1.01 -0.92 -0.86 -0.82 -0.72 0.63 0.71 3.44 3.53 3.91 4.20 4.28 4.53
0.5 of the way from Γ to V_2: -1.14 -1.11 -1.01 -0.89 -0.75 -0.68 -0.62 -0.56 0.65 0.72 2.81 3.19 3.33 3.54 4.17 4.30
The density of states per eV and atom, smeared by 0.1 eV, against the energy in eV from the valence top. An orbital's share counts only what lies in the atoms' spheres. Energies with no states are left out. Columns: total, B s, B p, Cu d, Br s, Br p, Br d, Pb s, Pb p, up, down.
-8.0: 0.03 0.00 0.00 0.00 0.00 0.00 0.00 0.02 0.00 0.01 0.01
-7.8: 0.27 0.00 0.00 0.00 0.01 0.02 0.00 0.15 0.00 0.14 0.14
-7.6: 0.39 0.00 0.00 0.00 0.01 0.03 0.00 0.22 0.00 0.20 0.20
-7.4: 0.21 0.00 0.00 0.00 0.01 0.02 0.00 0.11 0.00 0.11 0.10
-7.2: 0.48 0.09 0.00 0.00 0.05 0.14 0.01 0.05 0.00 0.24 0.24
-7.0: 0.57 0.12 0.00 0.00 0.07 0.18 0.01 0.02 0.00 0.28 0.29
-6.8: 0.04 0.01 0.00 0.00 0.00 0.01 0.00 0.00 0.00 0.02 0.02
-5.6: 0.01 0.00 0.00 0.00 0.00 0.00 0.00 0.00 0.00 0.01 0.00
-5.4: 0.08 0.00 0.00 0.01 0.00 0.03 0.00 0.00 0.00 0.06 0.02
-5.2: 0.16 0.00 0.00 0.02 0.00 0.06 0.00 0.00 0.00 0.08 0.07
-5.0: 0.43 0.00 0.03 0.04 0.01 0.17 0.00 0.00 0.00 0.27 0.16
-4.8: 1.29 0.00 0.14 0.12 0.02 0.55 0.01 0.00 0.00 0.69 0.60
-4.6: 1.18 0.00 0.12 0.17 0.02 0.48 0.01 0.00 0.00 0.69 0.49
-4.4: 0.34 0.00 0.02 0.06 0.01 0.13 0.00 0.00 0.00 0.19 0.15
-4.2: 0.23 0.00 0.01 0.04 0.00 0.09 0.00 0.00 0.00 0.15 0.08
-4.0: 0.53 0.00 0.01 0.05 0.00 0.22 0.00 0.00 0.00 0.25 0.28
-3.8: 0.61 0.00 0.02 0.06 0.00 0.24 0.00 0.00 0.00 0.29 0.32
-3.6: 0.68 0.00 0.01 0.11 0.00 0.26 0.00 0.00 0.01 0.33 0.35
-3.4: 0.96 0.00 0.01 0.17 0.00 0.37 0.00 0.00 0.02 0.44 0.52
-3.2: 0.93 0.00 0.01 0.22 0.00 0.33 0.00 0.00 0.02 0.48 0.45
-3.0: 0.88 0.00 0.01 0.20 0.00 0.32 0.00 0.00 0.02 0.41 0.46
-2.8: 1.05 0.00 0.01 0.30 0.00 0.37 0.00 0.00 0.02 0.53 0.52
-2.6: 1.18 0.00 0.00 0.43 0.00 0.38 0.00 0.00 0.02 0.61 0.57
-2.4: 1.46 0.00 0.00 0.52 0.00 0.50 0.00 0.00 0.01 0.87 0.59
-2.2: 1.60 0.00 0.01 0.44 0.00 0.63 0.00 0.00 0.01 0.81 0.79
-2.0: 1.77 0.00 0.01 0.37 0.00 0.80 0.00 0.01 0.01 0.81 0.96
-1.8: 2.00 0.00 0.01 0.31 0.00 1.00 0.00 0.01 0.01 0.90 1.10
-1.6: 1.60 0.00 0.00 0.17 0.00 0.87 0.00 0.01 0.01 0.75 0.84
-1.4: 1.07 0.00 0.00 0.11 0.00 0.59 0.00 0.01 0.00 0.51 0.56
-1.2: 1.26 0.00 0.00 0.14 0.00 0.70 0.00 0.02 0.00 0.67 0.59
-1.0: 1.21 0.00 0.00 0.13 0.00 0.68 0.00 0.03 0.01 0.64 0.58
-0.8: 0.97 0.00 0.00 0.16 0.00 0.51 0.00 0.04 0.00 0.40 0.57
-0.6: 0.71 0.00 0.00 0.10 0.00 0.38 0.00 0.04 0.00 0.37 0.34
-0.4: 0.25 0.00 0.00 0.05 0.00 0.13 0.00 0.01 0.00 0.19 0.06
-0.2: 0.06 0.00 0.00 0.02 0.00 0.03 0.00 0.00 0.00 0.06 0.00
0.0: 0.04 0.00 0.00 0.01 0.00 0.02 0.00 0.00 0.00 0.04 0.00
0.2: 0.01 0.00 0.00 0.00 0.00 0.00 0.00 0.00 0.00 0.00 0.00
0.4: 0.09 0.00 0.00 0.04 0.00 0.03 0.00 0.00 0.00 0.00 0.09
0.6: 0.18 0.00 0.00 0.09 0.00 0.06 0.00 0.00 0.00 0.00 0.18
0.8: 0.14 0.00 0.00 0.07 0.00 0.05 0.00 0.00 0.00 0.00 0.14
1.0: 0.07 0.00 0.00 0.03 0.00 0.03 0.00 0.00 0.00 0.00 0.07
1.2: 0.01 0.00 0.00 0.01 0.00 0.01 0.00 0.00 0.00 0.00 0.01
2.6: 0.06 0.00 0.00 0.00 0.00 0.00 0.00 0.00 0.02 0.03 0.03
2.8: 0.12 0.00 0.00 0.00 0.00 0.01 0.00 0.00 0.04 0.06 0.06
3.0: 0.17 0.00 0.01 0.00 0.01 0.02 0.00 0.00 0.05 0.09 0.08
3.2: 0.24 0.00 0.03 0.00 0.01 0.03 0.01 0.00 0.04 0.12 0.12
3.4: 0.45 0.00 0.10 0.00 0.00 0.07 0.02 0.00 0.03 0.23 0.22
3.6: 0.53 0.00 0.12 0.00 0.01 0.08 0.03 0.00 0.04 0.26 0.27
3.8: 0.25 0.00 0.02 0.00 0.01 0.04 0.01 0.00 0.06 0.12 0.12
4.0: 0.53 0.00 0.01 0.00 0.01 0.09 0.01 0.00 0.15 0.26 0.26
4.2: 0.38 0.00 0.00 0.00 0.01 0.06 0.01 0.00 0.12 0.19 0.19
4.4: 0.29 0.00 0.00 0.00 0.01 0.04 0.01 0.00 0.09 0.14 0.14
4.6: 0.35 0.00 0.00 0.00 0.00 0.05 0.01 0.00 0.11 0.18 0.17
4.8: 0.41 0.00 0.00 0.00 0.01 0.06 0.02 0.00 0.10 0.23 0.19
5.0: 0.47 0.01 0.00 0.00 0.02 0.08 0.02 0.00 0.09 0.22 0.25
5.2: 0.50 0.04 0.00 0.00 0.02 0.09 0.03 0.00 0.07 0.26 0.25
5.4: 0.45 0.05 0.00 0.00 0.02 0.09 0.03 0.00 0.01 0.24 0.21
5.6: 0.51 0.06 0.00 0.00 0.02 0.10 0.04 0.00 0.00 0.25 0.26
5.8: 0.31 0.02 0.00 0.00 0.01 0.06 0.02 0.00 0.00 0.15 0.15
6.0: 0.22 0.00 0.00 0.00 0.01 0.03 0.01 0.00 0.00 0.09 0.13
6.2: 0.17 0.00 0.00 0.00 0.01 0.01 0.01 0.00 0.00 0.08 0.09
6.4: 0.24 0.00 0.01 0.00 0.01 0.02 0.02 0.00 0.00 0.12 0.11
6.6: 0.55 0.00 0.05 0.00 0.02 0.04 0.05 0.00 0.00 0.28 0.27
6.8: 0.63 0.01 0.07 0.00 0.02 0.05 0.06 0.00 0.01 0.31 0.32
7.0: 0.53 0.00 0.05 0.00 0.02 0.05 0.05 0.00 0.01 0.27 0.26
7.2: 0.44 0.00 0.03 0.00 0.01 0.04 0.04 0.00 0.01 0.22 0.22
7.4: 0.55 0.00 0.07 0.00 0.01 0.06 0.07 0.00 0.01 0.28 0.27
7.6: 0.64 0.00 0.07 0.00 0.02 0.06 0.07 0.00 0.01 0.32 0.32

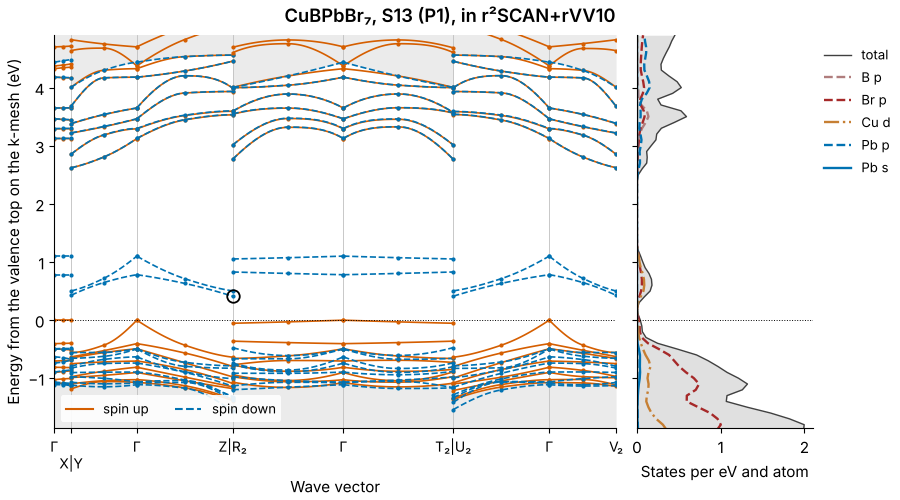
Bands and density of states of S13, in its cell of 20 atoms. The gap is 0.41 eV and indirect. The valence top lies at Γ with most weight on Br p, and the conduction bottom at Z with most on Cu d. Dots are calculated levels and lines join them in order of energy; only 16 bands round the valence top were kept for each spin, and any others lie in the grey areas. A ring marks the conduction bottom.

S157, an ordered state, has 20 atoms in the cell that was calculated.
Relaxed:
P-1; a 6.975, b 10.103, c 10.286, α 112.0, β 100.3, γ 108.9
Cu 2i 0.559 0.037 0.355
B 2i 0.341 0.521 0.221
Pb 2i 0.744 0.266 0.126
Br 2i 0.594 0.510 0.340
Br 2i 0.835 0.422 0.648
Br 2i 0.150 0.313 0.036
Br 2i 0.458 0.691 0.159
Br 2i 0.887 0.132 0.303
Br 2i 0.657 0.957 0.857
Br 2i 0.259 0.994 0.443
Cu has 4 Br at 2.40–2.46 Å; B has 4 Br at 2.01–2.04 Å; Pb has 7 Br at 2.86–3.27 Å.
By those neighbours, the Cu polyhedra share edges with one another and form isolated groups; no two B share an anion; the Pb polyhedra share edges with one another and form isolated groups. All the bonds between cations and anions together form a three-dimensional network.
Volume 29.88 Å³/atom. Energy +9.8 meV/atom above DFT's lowest, where the learned potential had +9.4 above its own lowest of these.
On the final k-mesh, 4×3×3, the largest force is 0.013 eV/Å.
The gap is 0.84 eV, and the smallest direct one 1.36 eV.
The valence top lies at k = (-0.250, 0.333, 0.000) in the calculated cell's axes in the up spin, and is 67% Br p and 32% Cu d. Its inverse masses along x, y and z are 0.61, 0.07 and 0.29 per electron mass.
The conduction bottom lies at k = (-0.250, 0.000, 0.333) in the calculated cell's axes in the down spin, and is 59% Cu d and 38% Br p. Its inverse masses along x, y and z are 0.67, 0.14 and 0.35 per electron mass.
The net moment's size is 2.00 μB for the 20 atoms, with Cu 0.45 and Br 0.00 to 0.23 in the atoms' spheres.
The relaxation and the bands in r²SCAN+rVV10 took 3344 s on 16 CPU cores (AMD EPYC).

S2, an ordered state, has 60 atoms in the cell that was calculated.
Its relaxation, from the learned potential's structure, with the volume in Å³/atom, the pressure in GPa, the largest force in eV/Å and the energy in meV/atom above the last step's:
29.436 +0.72 0.200 +1.53
29.907 +0.49 0.193 +1.30
29.796 0.00 0.054 +0.15
29.869 +0.01 0.028 0.00
Relaxed:
P1; a 6.976, b 9.175, c 30.548, α 97.1, β 91.4, γ 112.1
Cu 0.912 0.997 0.169
Cu 0.411 0.996 0.163
Cu 0.843 0.996 0.500
Cu 0.343 0.996 0.500
Cu 0.984 0.000 0.833
Cu 0.484 0.000 0.833
B 0.856 0.351 0.055
B 0.467 0.642 0.278
B 0.783 0.347 0.387
B 0.458 0.645 0.612
B 0.869 0.351 0.721
B 0.540 0.647 0.946
Pb 0.024 0.742 0.313
Pb 0.298 0.251 0.020
Pb 0.008 0.746 0.646
Pb 0.225 0.246 0.353
Pb 0.098 0.747 0.980
Pb 0.319 0.250 0.686
Br 0.751 0.182 0.192
Br 0.572 0.810 0.141
Br 0.187 0.457 0.271
Br 0.135 0.536 0.062
Br 0.012 0.014 0.277
Br 0.313 0.979 0.056
Br 0.423 0.838 0.264
Br 0.665 0.407 0.096
Br 0.658 0.586 0.237
Br 0.900 0.155 0.069
Br 0.062 0.799 0.159
Br 0.261 0.193 0.173
Br 0.654 0.693 0.011
Br 0.669 0.301 0.322
Br 0.689 0.182 0.525
Br 0.499 0.810 0.474
Br 0.403 0.691 0.677
Br 0.062 0.532 0.394
Br 0.693 0.842 0.598
Br 0.237 0.974 0.388
Br 0.283 0.018 0.611
Br 0.592 0.402 0.428
Br 0.203 0.590 0.571
Br 0.826 0.150 0.401
Br 0.993 0.799 0.493
Br 0.190 0.193 0.507
Br 0.580 0.688 0.343
Br 0.924 0.305 0.656
Br 0.828 0.186 0.859
Br 0.638 0.814 0.808
Br 0.261 0.462 0.938
Br 0.775 0.536 0.728
Br 0.087 0.019 0.944
Br 0.045 0.979 0.722
Br 0.497 0.843 0.931
Br 0.634 0.154 0.735
Br 0.732 0.591 0.905
Br 0.124 0.406 0.762
Br 0.137 0.803 0.826
Br 0.334 0.197 0.840
Br 0.552 0.461 0.604
Br 0.742 0.305 0.990
Cu has 4 Br at 2.40–2.42 Å; B has 4 Br at 2.01–2.05 Å; Pb has 7 Br at 2.87–3.42 Å.
By those neighbours, the Cu polyhedra share edges with one another and form chains; no two B share an anion; the Pb polyhedra share edges with one another and form chains. All the bonds between cations and anions together form chains and sheets.

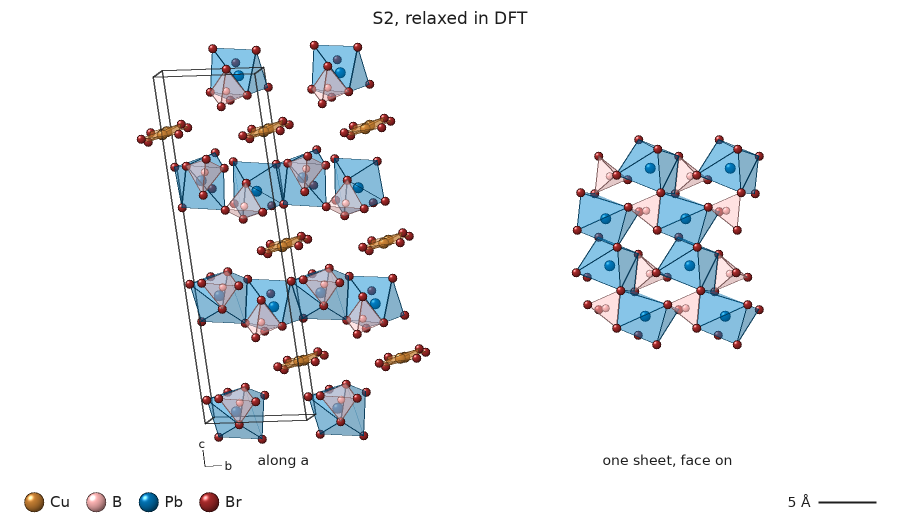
S2, relaxed in DFT, seen along a (left) and as one sheet, face on (right), with its conventional cell outlined. Polyhedra are drawn round Cu, B and Pb.

Volume 29.87 Å³/atom. Energy +1.2 meV/atom above DFT's lowest, where the learned potential had +0.5 above its own lowest of these.
On the final k-mesh, 4×3×1, the largest force is 0.019 eV/Å.
The gap is 0.57 eV, and the smallest direct one 1.39 eV.
The valence top lies at k = (0.000, 0.333, 0.000) in the calculated cell's axes in the up spin, and is 68% Br p and 31% Cu d. Its inverse masses along x, y and z are 1.90, 0.01 and -0.01 per electron mass.
The conduction bottom lies at k = (0.500, 0.333, 0.000) in the calculated cell's axes in the down spin, and is 61% Cu d and 37% Br p. Its inverse masses along x, y and z are 1.06, 0.05 and 0.01 per electron mass.
The net moment's size is 6.00 μB for the 60 atoms, with Cu 0.45 and Br 0.00 to 0.20 in the atoms' spheres.
The relaxation and the bands in r²SCAN+rVV10 took 20002 s on 16 CPU cores (AMD EPYC).
The density of states per eV and atom, smeared by 0.1 eV, against the energy in eV from the valence top. An orbital's share counts only what lies in the atoms' spheres. Energies with no states are left out. Columns: total, B s, B p, Cu d, Br s, Br p, Br d, Pb s, Pb p, up, down.
-8.0: 0.38 0.02 0.00 0.00 0.01 0.04 0.00 0.18 0.00 0.19 0.19
-7.8: 0.34 0.03 0.00 0.00 0.02 0.05 0.00 0.13 0.00 0.17 0.17
-7.6: 0.33 0.05 0.00 0.00 0.03 0.07 0.00 0.07 0.00 0.17 0.16
-7.4: 0.61 0.11 0.00 0.00 0.07 0.16 0.01 0.07 0.00 0.31 0.31
-7.2: 0.18 0.03 0.00 0.00 0.02 0.04 0.00 0.04 0.00 0.09 0.09
-5.4: 0.04 0.00 0.00 0.00 0.00 0.02 0.00 0.00 0.00 0.03 0.01
-5.2: 0.24 0.00 0.02 0.01 0.00 0.10 0.00 0.00 0.00 0.13 0.11
-5.0: 1.06 0.00 0.10 0.02 0.02 0.45 0.01 0.00 0.01 0.56 0.50
-4.8: 1.43 0.00 0.13 0.06 0.02 0.61 0.01 0.01 0.01 0.75 0.68
-4.6: 1.11 0.00 0.08 0.20 0.02 0.42 0.01 0.00 0.00 0.65 0.46
-4.4: 0.45 0.00 0.02 0.12 0.01 0.15 0.00 0.00 0.00 0.30 0.14
-4.2: 0.17 0.00 0.00 0.05 0.00 0.06 0.00 0.00 0.00 0.08 0.09
-4.0: 0.20 0.00 0.00 0.04 0.00 0.08 0.00 0.00 0.00 0.17 0.02
-3.8: 0.41 0.00 0.00 0.07 0.00 0.17 0.00 0.00 0.00 0.16 0.25
-3.6: 0.72 0.00 0.00 0.08 0.00 0.31 0.00 0.00 0.01 0.29 0.43
-3.4: 0.96 0.00 0.01 0.13 0.00 0.40 0.00 0.00 0.02 0.47 0.49
-3.2: 1.08 0.00 0.01 0.21 0.00 0.44 0.00 0.00 0.02 0.56 0.52
-3.0: 1.12 0.00 0.01 0.22 0.00 0.45 0.00 0.00 0.02 0.54 0.57
-2.8: 1.09 0.00 0.01 0.27 0.00 0.43 0.00 0.00 0.02 0.54 0.55
-2.6: 1.29 0.00 0.01 0.43 0.00 0.46 0.00 0.00 0.01 0.72 0.58
-2.4: 1.43 0.00 0.01 0.52 0.00 0.49 0.00 0.00 0.01 0.73 0.70
-2.2: 1.29 0.00 0.00 0.46 0.00 0.46 0.00 0.00 0.01 0.64 0.66
-2.0: 1.42 0.00 0.01 0.33 0.00 0.63 0.00 0.01 0.01 0.69 0.73
-1.8: 1.69 0.00 0.00 0.26 0.00 0.86 0.00 0.01 0.01 0.81 0.88
-1.6: 1.63 0.00 0.00 0.20 0.00 0.87 0.00 0.02 0.01 0.80 0.83
-1.4: 1.63 0.00 0.00 0.19 0.00 0.90 0.00 0.02 0.01 0.81 0.82
-1.2: 1.64 0.00 0.00 0.18 0.00 0.91 0.00 0.04 0.01 0.81 0.82
-1.0: 1.26 0.00 0.00 0.20 0.00 0.67 0.00 0.04 0.01 0.62 0.65
-0.8: 0.55 0.00 0.00 0.13 0.00 0.27 0.00 0.01 0.00 0.13 0.42
-0.6: 0.20 0.00 0.00 0.05 0.00 0.09 0.00 0.00 0.00 0.10 0.10
-0.4: 0.23 0.00 0.00 0.06 0.00 0.12 0.00 0.00 0.00 0.23 0.00
-0.2: 0.12 0.00 0.00 0.03 0.00 0.06 0.00 0.00 0.00 0.12 0.00
0.0: 0.05 0.00 0.00 0.01 0.00 0.03 0.00 0.00 0.00 0.05 0.00
0.4: 0.01 0.00 0.00 0.01 0.00 0.00 0.00 0.00 0.00 0.00 0.01
0.6: 0.13 0.00 0.00 0.06 0.00 0.04 0.00 0.00 0.00 0.00 0.13
0.8: 0.24 0.00 0.00 0.11 0.00 0.08 0.00 0.00 0.00 0.00 0.24
1.0: 0.10 0.00 0.00 0.05 0.00 0.04 0.00 0.00 0.00 0.00 0.10
1.2: 0.02 0.00 0.00 0.01 0.00 0.01 0.00 0.00 0.00 0.00 0.02
3.0: 0.08 0.00 0.00 0.00 0.00 0.01 0.00 0.00 0.02 0.04 0.04
3.2: 0.28 0.01 0.00 0.00 0.01 0.03 0.01 0.00 0.08 0.14 0.14
3.4: 0.42 0.01 0.01 0.00 0.01 0.05 0.01 0.00 0.13 0.21 0.21
3.6: 0.27 0.01 0.00 0.00 0.01 0.04 0.01 0.00 0.08 0.14 0.13
3.8: 0.58 0.01 0.01 0.00 0.01 0.08 0.02 0.00 0.18 0.29 0.29
4.0: 0.76 0.01 0.01 0.00 0.02 0.12 0.03 0.00 0.22 0.38 0.38
4.2: 0.44 0.02 0.01 0.00 0.01 0.07 0.02 0.00 0.11 0.22 0.22
4.4: 0.39 0.04 0.00 0.00 0.01 0.07 0.02 0.00 0.06 0.20 0.19
4.6: 0.46 0.06 0.01 0.00 0.02 0.09 0.03 0.00 0.05 0.23 0.23
4.8: 0.32 0.04 0.01 0.00 0.01 0.06 0.02 0.00 0.02 0.16 0.16
5.0: 0.25 0.01 0.02 0.00 0.01 0.04 0.02 0.00 0.01 0.14 0.11
5.2: 0.42 0.01 0.05 0.00 0.02 0.06 0.03 0.00 0.01 0.21 0.21
5.4: 0.61 0.01 0.09 0.00 0.03 0.08 0.05 0.00 0.01 0.31 0.30
5.6: 0.74 0.01 0.12 0.00 0.03 0.10 0.07 0.00 0.01 0.37 0.37
5.8: 0.73 0.00 0.13 0.00 0.02 0.11 0.07 0.00 0.02 0.36 0.37
6.0: 0.59 0.00 0.11 0.00 0.02 0.09 0.06 0.00 0.02 0.29 0.30
6.2: 0.45 0.00 0.08 0.00 0.01 0.08 0.04 0.00 0.01 0.22 0.22
6.4: 0.26 0.00 0.03 0.00 0.01 0.05 0.02 0.00 0.01 0.12 0.14
6.6: 0.38 0.00 0.02 0.00 0.00 0.05 0.03 0.00 0.01 0.18 0.19
6.8: 0.33 0.00 0.01 0.00 0.00 0.04 0.03 0.00 0.00 0.17 0.16
7.0: 0.33 0.00 0.01 0.00 0.01 0.04 0.02 0.00 0.00 0.17 0.16
7.2: 0.37 0.00 0.01 0.00 0.01 0.04 0.02 0.00 0.00 0.19 0.18

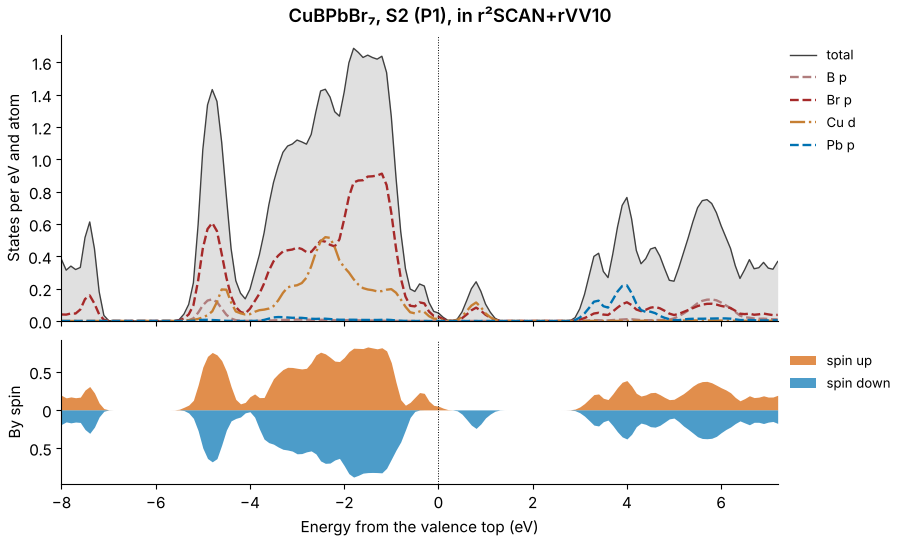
Density of states of S2, smeared by 0.1 eV. The gap on the k-mesh is 0.57 eV. The valence top has most weight on Br p, and the conduction bottom on Cu d. No bands along a path were calculated for this cell of 60 atoms.

S3, an ordered state, has 20 atoms in the cell that was calculated.
Its relaxation, from the learned potential's structure, with the volume in Å³/atom, the pressure in GPa, the largest force in eV/Å and the energy in meV/atom above the last step's:
28.191 +0.77 0.274 +1.60
28.758 +0.40 0.274 +1.22
28.648 +0.01 0.016 0.00
Relaxed:
P-1; a 6.416, b 9.611, c 10.359, α 98.7, β 102.6, γ 108.9
Cu 2i 0.538 0.018 0.339
B 2i 0.339 0.511 0.233
Pb 2i 0.664 0.265 0.088
Br 2i 0.503 0.394 0.335
Br 2i 0.909 0.461 0.690
Br 2i 0.196 0.390 0.034
Br 2i 0.574 0.716 0.243
Br 2i 0.877 0.128 0.271
Br 2i 0.713 0.007 0.888
Br 2i 0.225 0.952 0.434
Cu has 4 Br at 2.37–2.47 Å; B has 4 Br at 2.00–2.05 Å; Pb has 5 Br at 2.83–3.25 Å.
By those neighbours, the Cu polyhedra share edges with one another and form isolated groups; no two B share an anion; the Pb polyhedra share edges with one another and form isolated groups. All the bonds between cations and anions together form sheets.

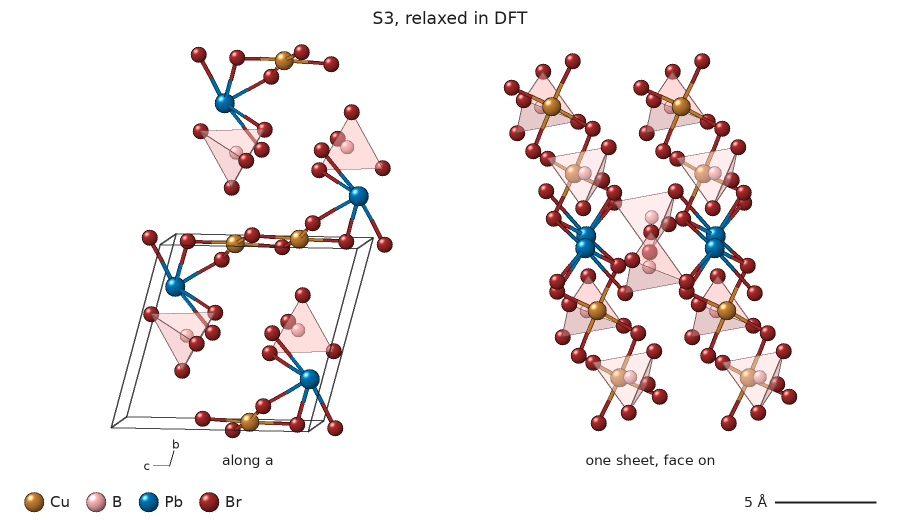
S3, relaxed in DFT, seen along a (left) and as one sheet, face on (right), with its conventional cell outlined. Polyhedra are drawn round B.

Volume 28.65 Å³/atom. Energy 0.0 meV/atom above DFT's lowest, where the learned potential had +1.1 above its own lowest of these.
On the final k-mesh, 4×3×3, the largest force is 0.016 eV/Å.
The gap is 0.74 eV, and the smallest direct one 1.29 eV.
The valence top lies at k = (-0.250, 0.333, 0.000) in the calculated cell's axes in the up spin, and is 68% Br p and 31% Cu d. Its inverse masses along x, y and z are 0.42, 0.13 and 1.00 per electron mass.
The conduction bottom lies at U in the down spin, and is 58% Cu d and 40% Br p. Its inverse masses along x, y and z are 0.25, 0.09 and 0.23 per electron mass.
The net moment's size is 2.00 μB for the 20 atoms, with Cu 0.45 and Br 0.00 to 0.23 in the atoms' spheres.
The relaxation and the bands in r²SCAN+rVV10 took 2948 s on 16 CPU cores (AMD EPYC).
The bands nearest the valence top, in eV from it, for the up spin:
Γ: -1.06 -1.05 -1.01 -0.96 -0.83 -0.75 -0.18 -0.08 3.38 3.60 3.73 4.02 4.03 4.09 4.62 4.72
X: -1.03 -0.96 -0.96 -0.89 -0.81 -0.77 -0.33 -0.02 3.10 3.52 3.71 3.93 4.05 4.21 4.83 4.85
Y: -1.16 -1.09 -1.01 -0.97 -0.94 -0.80 -0.21 -0.19 3.23 3.57 3.73 3.99 4.08 4.32 4.78 4.80
Z: -1.13 -1.11 -0.92 -0.90 -0.83 -0.79 -0.15 -0.08 3.46 3.58 3.60 3.92 4.05 4.13 4.67 4.75
R: -1.09 -0.99 -0.95 -0.93 -0.74 -0.70 -0.27 -0.24 3.04 3.40 3.81 3.85 4.22 4.22 4.56 4.75
T: -1.15 -1.11 -1.05 -1.01 -0.83 -0.76 -0.21 -0.19 3.51 3.58 3.77 3.92 4.08 4.24 4.66 4.84
U: -1.12 -1.07 -0.97 -0.90 -0.80 -0.67 -0.36 -0.04 3.17 3.45 3.80 3.86 4.14 4.16 4.62 4.69
V: -1.01 -1.00 -0.89 -0.86 -0.83 -0.74 -0.28 -0.25 3.28 3.46 3.73 3.85 4.08 4.24 4.66 4.85
0.5 of the way from Γ to X: -1.08 -0.98 -0.96 -0.90 -0.84 -0.78 -0.27 0.00 3.17 3.64 3.77 3.86 4.07 4.19 4.75 4.83
0.5 of the way from Y to Γ: -1.09 -1.05 -1.04 -0.98 -0.88 -0.77 -0.20 -0.13 3.30 3.58 3.73 4.00 4.05 4.21 4.71 4.76
0.5 of the way from Γ to Z: -1.12 -1.01 -0.98 -0.94 -0.86 -0.78 -0.16 -0.08 3.41 3.56 3.69 3.93 4.07 4.12 4.66 4.77
0.5 of the way from R to Γ: -1.12 -1.05 -0.94 -0.88 -0.81 -0.74 -0.30 -0.10 3.05 3.55 3.82 4.00 4.02 4.27 4.73 4.74
0.5 of the way from Γ to T: -1.11 -1.07 -1.01 -0.96 -0.90 -0.79 -0.18 -0.13 3.43 3.59 3.72 3.97 4.00 4.17 4.65 4.78
0.5 of the way from U to Γ: -1.14 -1.08 -0.96 -0.88 -0.78 -0.71 -0.27 -0.01 3.14 3.59 3.82 3.88 3.99 4.27 4.73 4.79
0.5 of the way from Γ to V: -1.09 -1.00 -0.96 -0.90 -0.87 -0.75 -0.32 -0.08 3.09 3.61 3.80 3.90 4.08 4.22 4.76 4.87
The bands nearest the valence top, in eV from it, for the down spin:
Γ: -1.07 -1.05 -0.97 -0.91 -0.88 -0.82 -0.66 -0.65 0.92 0.98 3.38 3.61 3.75 4.05 4.06 4.11
X: -1.15 -1.08 -0.87 -0.84 -0.79 -0.75 -0.66 -0.64 0.76 1.04 3.12 3.54 3.72 3.95 4.07 4.23
Y: -1.07 -1.03 -0.99 -0.98 -0.90 -0.88 -0.74 -0.70 0.89 0.91 3.23 3.58 3.74 4.00 4.10 4.35
Z: -1.18 -1.17 -0.98 -0.97 -0.80 -0.73 -0.68 -0.60 0.93 0.97 3.47 3.60 3.61 3.94 4.06 4.16
R: -1.17 -1.16 -1.00 -0.93 -0.82 -0.78 -0.61 -0.54 0.83 0.85 3.06 3.42 3.82 3.86 4.23 4.24
T: -1.19 -1.12 -1.05 -1.02 -0.86 -0.79 -0.67 -0.62 0.89 0.90 3.52 3.60 3.78 3.93 4.11 4.26
U: -1.17 -1.12 -1.00 -0.98 -0.80 -0.76 -0.64 -0.54 0.74 1.03 3.18 3.47 3.82 3.87 4.16 4.18
V: -1.13 -1.01 -0.93 -0.91 -0.76 -0.75 -0.69 -0.59 0.83 0.83 3.30 3.47 3.74 3.87 4.09 4.26
0.5 of the way from Γ to X: -1.19 -1.08 -0.92 -0.91 -0.80 -0.77 -0.67 -0.64 0.81 1.06 3.18 3.65 3.78 3.88 4.09 4.21
0.5 of the way from Y to Γ: -1.11 -1.08 -1.00 -0.93 -0.88 -0.84 -0.71 -0.67 0.90 0.94 3.31 3.59 3.75 4.02 4.08 4.24
0.5 of the way from Γ to Z: -1.13 -1.06 -0.96 -0.94 -0.82 -0.81 -0.70 -0.61 0.93 0.98 3.42 3.57 3.71 3.96 4.08 4.15
0.5 of the way from R to Γ: -1.14 -1.03 -1.01 -0.96 -0.85 -0.76 -0.67 -0.58 0.78 1.00 3.06 3.56 3.83 4.02 4.04 4.29
0.5 of the way from Γ to T: -1.12 -1.04 -1.02 -0.95 -0.86 -0.81 -0.73 -0.63 0.91 0.94 3.44 3.60 3.74 4.00 4.02 4.19
0.5 of the way from U to Γ: -1.17 -1.07 -1.03 -0.97 -0.85 -0.76 -0.63 -0.56 0.80 1.05 3.15 3.60 3.84 3.90 4.01 4.29
0.5 of the way from Γ to V: -1.13 -0.98 -0.97 -0.91 -0.82 -0.78 -0.72 -0.61 0.77 1.00 3.10 3.62 3.82 3.93 4.11 4.24
The density of states per eV and atom, smeared by 0.1 eV, against the energy in eV from the valence top. An orbital's share counts only what lies in the atoms' spheres. Energies with no states are left out. Columns: total, B s, B p, Cu s, Cu d, Br s, Br p, Br d, Pb s, Pb p, up, down.
-8.0: 0.31 0.01 0.00 0.00 0.00 0.01 0.03 0.00 0.16 0.00 0.16 0.15
-7.8: 0.49 0.01 0.00 0.00 0.00 0.02 0.04 0.00 0.25 0.00 0.25 0.24
-7.6: 0.18 0.00 0.00 0.00 0.00 0.01 0.01 0.00 0.09 0.00 0.08 0.09
-7.4: 0.17 0.03 0.00 0.00 0.00 0.02 0.05 0.00 0.01 0.00 0.08 0.08
-7.2: 0.73 0.14 0.00 0.00 0.00 0.09 0.20 0.01 0.05 0.00 0.37 0.37
-7.0: 0.11 0.02 0.00 0.00 0.00 0.01 0.03 0.00 0.01 0.00 0.05 0.05
-5.2: 0.03 0.00 0.00 0.00 0.00 0.00 0.01 0.00 0.00 0.00 0.02 0.01
-5.0: 0.47 0.00 0.03 0.02 0.01 0.01 0.19 0.00 0.00 0.00 0.28 0.18
-4.8: 1.12 0.00 0.09 0.03 0.03 0.02 0.47 0.01 0.00 0.01 0.57 0.55
-4.6: 1.26 0.00 0.10 0.02 0.11 0.02 0.51 0.01 0.00 0.00 0.69 0.57
-4.4: 1.12 0.00 0.08 0.02 0.16 0.02 0.44 0.01 0.00 0.00 0.65 0.46
-4.2: 0.46 0.00 0.02 0.01 0.11 0.01 0.16 0.00 0.00 0.00 0.27 0.19
-4.0: 0.09 0.00 0.00 0.00 0.02 0.00 0.04 0.00 0.00 0.00 0.05 0.04
-3.8: 0.44 0.00 0.00 0.00 0.05 0.00 0.18 0.00 0.00 0.01 0.25 0.19
-3.6: 0.78 0.00 0.01 0.00 0.10 0.00 0.32 0.00 0.00 0.01 0.38 0.41
-3.4: 0.86 0.00 0.01 0.01 0.13 0.01 0.36 0.00 0.00 0.02 0.37 0.49
-3.2: 0.91 0.00 0.01 0.00 0.18 0.00 0.36 0.00 0.00 0.02 0.44 0.47
-3.0: 0.98 0.00 0.01 0.00 0.22 0.01 0.38 0.00 0.00 0.01 0.48 0.50
-2.8: 1.01 0.00 0.01 0.00 0.26 0.00 0.38 0.00 0.00 0.01 0.52 0.49
-2.6: 1.25 0.00 0.01 0.00 0.37 0.01 0.45 0.00 0.01 0.01 0.68 0.57
-2.4: 1.27 0.00 0.01 0.00 0.43 0.01 0.44 0.00 0.01 0.01 0.67 0.61
-2.2: 1.30 0.00 0.01 0.00 0.46 0.00 0.45 0.00 0.01 0.01 0.68 0.62
-2.0: 1.35 0.00 0.01 0.00 0.38 0.00 0.54 0.00 0.01 0.01 0.64 0.71
-1.8: 1.47 0.00 0.01 0.00 0.31 0.00 0.68 0.00 0.01 0.01 0.71 0.77
-1.6: 1.58 0.00 0.01 0.00 0.26 0.00 0.79 0.00 0.02 0.01 0.76 0.82
-1.4: 1.65 0.00 0.00 0.00 0.21 0.00 0.89 0.00 0.02 0.01 0.78 0.87
-1.2: 1.56 0.00 0.00 0.00 0.16 0.00 0.88 0.00 0.03 0.01 0.78 0.78
-1.0: 1.41 0.00 0.00 0.00 0.16 0.00 0.80 0.00 0.02 0.01 0.74 0.67
-0.8: 1.10 0.00 0.00 0.00 0.19 0.00 0.60 0.00 0.01 0.00 0.51 0.59
-0.6: 0.50 0.00 0.00 0.00 0.10 0.00 0.27 0.00 0.00 0.00 0.10 0.40
-0.4: 0.14 0.00 0.00 0.00 0.03 0.00 0.08 0.00 0.00 0.00 0.10 0.04
-0.2: 0.28 0.00 0.00 0.00 0.07 0.00 0.14 0.00 0.00 0.00 0.27 0.00
0.0: 0.11 0.00 0.00 0.00 0.03 0.00 0.06 0.00 0.00 0.00 0.11 0.00
0.2: 0.01 0.00 0.00 0.00 0.00 0.00 0.00 0.00 0.00 0.00 0.01 0.00
0.6: 0.03 0.00 0.00 0.00 0.01 0.00 0.01 0.00 0.00 0.00 0.00 0.03
0.8: 0.24 0.00 0.00 0.00 0.11 0.00 0.08 0.00 0.00 0.00 0.00 0.24
1.0: 0.22 0.00 0.00 0.00 0.10 0.00 0.08 0.00 0.00 0.00 0.00 0.22
1.2: 0.02 0.00 0.00 0.00 0.01 0.00 0.01 0.00 0.00 0.00 0.00 0.02
3.0: 0.08 0.00 0.00 0.00 0.00 0.00 0.01 0.00 0.00 0.03 0.05 0.04
3.2: 0.23 0.00 0.00 0.00 0.00 0.01 0.03 0.01 0.00 0.07 0.12 0.11
3.4: 0.34 0.00 0.00 0.00 0.00 0.01 0.04 0.01 0.00 0.11 0.18 0.17
3.6: 0.44 0.00 0.01 0.00 0.00 0.01 0.06 0.01 0.00 0.14 0.22 0.22
3.8: 0.57 0.00 0.00 0.00 0.00 0.01 0.08 0.02 0.00 0.18 0.29 0.28
4.0: 0.63 0.01 0.01 0.00 0.00 0.01 0.10 0.02 0.00 0.19 0.32 0.31
4.2: 0.59 0.01 0.01 0.00 0.00 0.01 0.09 0.02 0.00 0.18 0.29 0.30
4.4: 0.14 0.00 0.00 0.00 0.00 0.00 0.02 0.01 0.00 0.04 0.06 0.08
4.6: 0.29 0.04 0.00 0.01 0.00 0.01 0.05 0.02 0.00 0.02 0.16 0.13
4.8: 0.58 0.10 0.01 0.01 0.00 0.03 0.12 0.04 0.00 0.03 0.28 0.30
5.0: 0.12 0.02 0.00 0.00 0.00 0.01 0.03 0.01 0.00 0.01 0.06 0.07
5.2: 0.23 0.01 0.02 0.03 0.00 0.01 0.03 0.02 0.00 0.00 0.15 0.08
5.4: 0.64 0.01 0.06 0.07 0.01 0.03 0.09 0.05 0.00 0.01 0.33 0.31
5.6: 0.81 0.01 0.10 0.05 0.01 0.03 0.11 0.07 0.00 0.01 0.37 0.43
5.8: 0.55 0.01 0.09 0.02 0.00 0.02 0.08 0.05 0.00 0.01 0.26 0.29
6.0: 0.54 0.01 0.10 0.02 0.00 0.02 0.07 0.05 0.00 0.01 0.28 0.27
6.2: 0.69 0.01 0.14 0.03 0.00 0.02 0.10 0.07 0.00 0.01 0.35 0.34
6.4: 0.42 0.00 0.08 0.02 0.00 0.01 0.06 0.04 0.00 0.01 0.20 0.22
6.6: 0.09 0.00 0.02 0.01 0.00 0.00 0.01 0.01 0.00 0.00 0.04 0.05
6.8: 0.06 0.00 0.01 0.00 0.00 0.00 0.01 0.01 0.00 0.00 0.03 0.03
7.0: 0.30 0.00 0.02 0.00 0.00 0.00 0.04 0.03 0.00 0.00 0.15 0.15
7.2: 0.41 0.00 0.02 0.00 0.00 0.01 0.06 0.03 0.00 0.00 0.21 0.20
7.4: 0.35 0.00 0.02 0.00 0.00 0.01 0.05 0.03 0.00 0.00 0.18 0.17
7.6: 0.46 0.00 0.01 0.00 0.00 0.01 0.04 0.04 0.00 0.01 0.24 0.22
7.8: 0.46 0.00 0.01 0.00 0.00 0.01 0.04 0.04 0.00 0.00 0.23 0.23

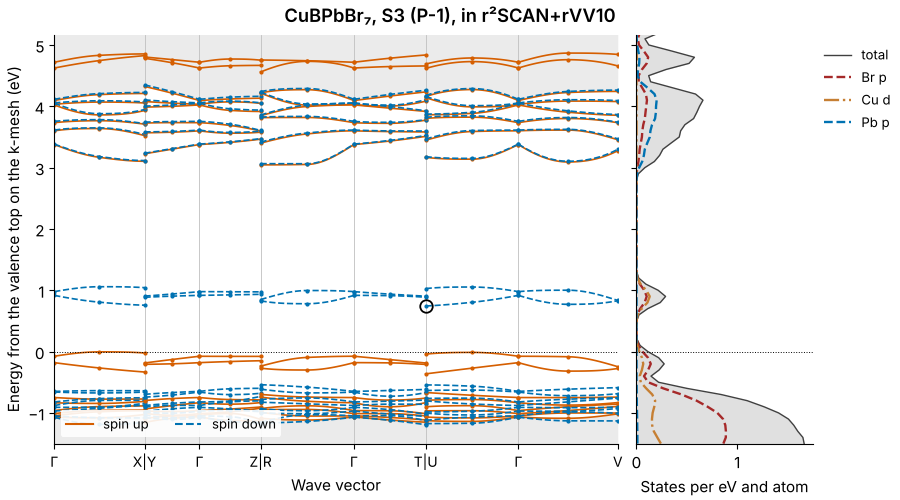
Bands and density of states of S3, in its cell of 20 atoms. The gap is 0.74 eV and indirect. The valence top lies at k = (-0.25, 0.33, 0.00) in the calculated cell's axes with most weight on Br p, and the conduction bottom at U with most on Cu d. Dots are calculated levels and lines join them in order of energy; only 16 bands round the valence top were kept for each spin, and any others lie in the grey areas. A ring marks the conduction bottom.

S4, an ordered state, has 60 atoms in the cell that was calculated.
Its relaxation, from the learned potential's structure, with the volume in Å³/atom, the pressure in GPa, the largest force in eV/Å and the energy in meV/atom above the last step's:
30.473 +0.56 0.202 +1.22
31.086 +0.19 0.201 +1.01
30.877 +0.09 0.045 +0.01
30.977 -0.04 0.039 -0.03
31.090 -0.09 0.022 0.00
Relaxed:
P1; a 4.273, b 18.612, c 24.183, α 103.8, β 91.2, γ 92.2
Cu 0.630 0.866 0.503
Cu 0.293 0.033 0.503
Cu 0.945 0.199 0.504
Cu 0.625 0.367 0.504
Cu 0.300 0.534 0.503
Cu 0.984 0.702 0.505
B 0.952 0.390 0.263
B 0.184 0.224 0.747
B 0.727 0.720 0.262
B 0.386 0.559 0.747
B 0.704 0.051 0.256
B 0.102 0.891 0.743
Pb 0.807 0.090 0.071
Pb 0.296 0.524 0.936
Pb 0.796 0.422 0.073
Pb 0.294 0.857 0.934
Pb 0.799 0.756 0.072
Pb 0.304 0.189 0.934
Br 0.303 0.284 0.820
Br 0.292 0.124 0.723
Br 0.863 0.939 0.696
Br 0.778 0.459 0.861
Br 0.945 0.114 0.564
Br 0.815 0.153 0.283
Br 0.816 0.329 0.190
Br 0.474 0.000 0.303
Br 0.327 0.157 0.146
Br 0.823 0.231 0.035
Br 0.625 0.950 0.441
Br 0.308 0.951 0.566
Br 0.278 0.117 0.441
Br 0.278 0.383 0.972
Br 0.265 0.618 0.819
Br 0.287 0.456 0.726
Br 0.954 0.269 0.697
Br 0.775 0.791 0.858
Br 0.287 0.449 0.565
Br 0.859 0.491 0.285
Br 0.828 0.661 0.189
Br 0.179 0.345 0.314
Br 0.314 0.487 0.148
Br 0.816 0.564 0.037
Br 0.949 0.282 0.441
Br 0.597 0.281 0.564
Br 0.657 0.454 0.444
Br 0.278 0.716 0.971
Br 0.257 0.949 0.815
Br 0.188 0.790 0.718
Br 0.604 0.606 0.697
Br 0.785 0.123 0.859
Br 0.628 0.782 0.564
Br 0.859 0.821 0.286
Br 0.826 0.996 0.184
Br 0.491 0.674 0.312
Br 0.318 0.821 0.147
Br 0.816 0.897 0.034
Br 0.302 0.617 0.441
Br 0.984 0.620 0.567
Br 0.990 0.787 0.443
Br 0.289 0.048 0.970
Cu has 4 Br at 2.40–2.42 Å; B has 3 Br at 1.89–1.91 Å; Pb has 5 Br at 2.87–3.20 Å.
By those neighbours, the Cu polyhedra share edges with one another and form chains; no two B share an anion; the Pb polyhedra share edges with one another and form chains. All the bonds between cations and anions together form isolated groups and chains.

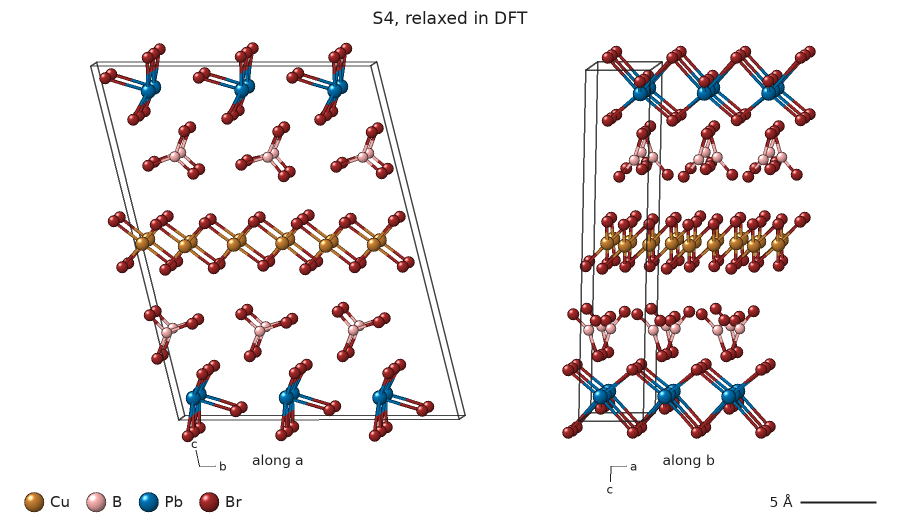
S4, relaxed in DFT, seen along a (left) and along b (right), with its conventional cell outlined.

Volume 31.09 Å³/atom. Energy +0.9 meV/atom above DFT's lowest, where the learned potential had +1.2 above its own lowest of these.
On the final k-mesh, 6×2×1, the largest force is 0.021 eV/Å.
The gap is 0.38 eV, and the smallest direct one 0.96 eV.
The valence top lies at k = (0.000, 0.000, 0.000) in the calculated cell's axes in the up spin, and is 70% Br p and 30% Cu d. Its inverse masses along x, y and z are 0.65, 2.58 and 0.00 per electron mass.
The conduction bottom lies at k = (0.500, 0.500, 0.000) in the calculated cell's axes in the down spin, and is 62% Cu d and 36% Br p. Its inverse masses along x, y and z are 0.19, 0.67 and 0.00 per electron mass.
The net moment's size is 6.00 μB for the 60 atoms, with Cu 0.46 and Br 0.00 to 0.21 in the atoms' spheres.
The relaxation and the bands in r²SCAN+rVV10 took 23998 s on 16 CPU cores (AMD EPYC).
The bands nearest the valence top, in eV from it, for the up spin:
Γ: -0.67 -0.65 -0.64 -0.59 -0.59 -0.53 -0.44 0.00 2.66 2.68 3.08 3.15 3.19 3.19 3.27 3.30
X: -0.82 -0.78 -0.70 -0.67 -0.66 -0.62 -0.40 -0.02 3.22 3.23 3.35 3.36 3.50 3.53 3.55 3.57
Y: -0.66 -0.65 -0.63 -0.59 -0.58 -0.53 -0.44 0.00 2.66 2.67 3.09 3.16 3.19 3.19 3.27 3.30
Z: -0.61 -0.58 -0.57 -0.56 -0.51 -0.50 -0.26 -0.25 2.79 2.97 2.98 3.02 3.15 3.17 3.27 3.31
R_2: -0.82 -0.79 -0.76 -0.74 -0.48 -0.47 -0.27 -0.25 2.97 3.04 3.43 3.46 3.48 3.51 3.54 3.57
T_2: -0.61 -0.58 -0.58 -0.56 -0.50 -0.50 -0.26 -0.25 2.79 2.97 2.98 3.02 3.15 3.17 3.27 3.30
U_2: -0.81 -0.80 -0.76 -0.74 -0.48 -0.47 -0.27 -0.25 2.97 3.04 3.42 3.47 3.49 3.50 3.54 3.56
V_2: -0.81 -0.78 -0.70 -0.67 -0.66 -0.63 -0.40 -0.02 3.22 3.23 3.35 3.35 3.50 3.54 3.55 3.57
0.2 of the way from Γ to X: -0.63 -0.62 -0.59 -0.57 -0.56 -0.54 -0.46 -0.05 2.75 2.77 3.17 3.22 3.23 3.26 3.35 3.37
0.4 of the way from Γ to X: -0.68 -0.66 -0.61 -0.60 -0.50 -0.49 -0.35 -0.17 2.90 2.96 3.30 3.32 3.33 3.38 3.45 3.50
0.6 of the way from Γ to X: -0.77 -0.74 -0.69 -0.66 -0.54 -0.44 -0.34 -0.18 3.00 3.11 3.35 3.38 3.45 3.48 3.53 3.57
0.8 of the way from Γ to X: -0.78 -0.77 -0.74 -0.69 -0.60 -0.52 -0.41 -0.06 3.09 3.23 3.34 3.41 3.50 3.52 3.55 3.59
0.2 of the way from Y to Γ: -0.66 -0.65 -0.63 -0.59 -0.58 -0.53 -0.44 0.00 2.66 2.68 3.09 3.16 3.19 3.19 3.27 3.30
0.4 of the way from Y to Γ: -0.67 -0.65 -0.64 -0.59 -0.58 -0.53 -0.44 0.00 2.66 2.68 3.09 3.16 3.19 3.19 3.27 3.30
0.6 of the way from Y to Γ: -0.67 -0.65 -0.64 -0.59 -0.58 -0.53 -0.44 0.00 2.66 2.68 3.09 3.15 3.19 3.19 3.27 3.30
0.8 of the way from Y to Γ: -0.67 -0.65 -0.64 -0.59 -0.58 -0.53 -0.44 0.00 2.66 2.68 3.09 3.15 3.19 3.19 3.27 3.30
0.2 of the way from Γ to Z: -0.66 -0.62 -0.61 -0.59 -0.58 -0.53 -0.44 -0.01 2.65 2.71 3.08 3.15 3.17 3.20 3.27 3.30
0.4 of the way from Γ to Z: -0.65 -0.61 -0.58 -0.57 -0.54 -0.53 -0.45 -0.04 2.67 2.76 3.08 3.15 3.16 3.19 3.27 3.30
0.6 of the way from Γ to Z: -0.63 -0.60 -0.57 -0.56 -0.54 -0.47 -0.44 -0.10 2.71 2.83 3.06 3.11 3.15 3.19 3.27 3.29
0.8 of the way from Γ to Z: -0.62 -0.59 -0.57 -0.56 -0.52 -0.48 -0.35 -0.17 2.76 2.91 3.03 3.05 3.15 3.17 3.27 3.30
0.2 of the way from R_2 to Γ: -0.82 -0.77 -0.73 -0.69 -0.56 -0.52 -0.43 -0.06 2.93 3.14 3.39 3.44 3.48 3.51 3.54 3.57
0.4 of the way from R_2 to Γ: -0.74 -0.73 -0.66 -0.64 -0.62 -0.60 -0.41 -0.03 2.92 3.24 3.27 3.41 3.44 3.46 3.54 3.58
0.6 of the way from R_2 to Γ: -0.66 -0.64 -0.62 -0.57 -0.55 -0.46 -0.34 -0.17 2.88 3.05 3.26 3.32 3.34 3.37 3.46 3.51
0.8 of the way from R_2 to Γ: -0.63 -0.62 -0.58 -0.56 -0.53 -0.47 -0.44 -0.10 2.75 2.80 3.17 3.21 3.23 3.26 3.35 3.37
0.2 of the way from Γ to T_2: -0.66 -0.63 -0.61 -0.59 -0.58 -0.53 -0.44 -0.01 2.65 2.71 3.08 3.15 3.18 3.20 3.27 3.30
0.4 of the way from Γ to T_2: -0.65 -0.61 -0.58 -0.57 -0.54 -0.53 -0.45 -0.04 2.67 2.76 3.08 3.15 3.16 3.20 3.27 3.29
0.6 of the way from Γ to T_2: -0.63 -0.60 -0.57 -0.56 -0.54 -0.47 -0.44 -0.10 2.71 2.83 3.06 3.11 3.16 3.19 3.27 3.29
0.8 of the way from Γ to T_2: -0.61 -0.59 -0.57 -0.56 -0.52 -0.48 -0.34 -0.17 2.76 2.91 3.03 3.05 3.15 3.18 3.27 3.30
0.2 of the way from U_2 to Γ: -0.82 -0.77 -0.73 -0.69 -0.56 -0.52 -0.43 -0.06 2.93 3.14 3.39 3.45 3.48 3.51 3.54 3.57
0.4 of the way from U_2 to Γ: -0.74 -0.73 -0.67 -0.64 -0.61 -0.60 -0.41 -0.03 2.92 3.24 3.27 3.41 3.44 3.46 3.54 3.58
0.6 of the way from U_2 to Γ: -0.66 -0.65 -0.62 -0.57 -0.55 -0.45 -0.34 -0.17 2.88 3.05 3.26 3.32 3.34 3.37 3.46 3.51
0.8 of the way from U_2 to Γ: -0.63 -0.62 -0.58 -0.56 -0.54 -0.47 -0.44 -0.10 2.75 2.80 3.17 3.21 3.23 3.26 3.35 3.37
0.2 of the way from Γ to V_2: -0.63 -0.62 -0.59 -0.56 -0.56 -0.54 -0.45 -0.05 2.75 2.77 3.17 3.22 3.23 3.26 3.35 3.37
0.4 of the way from Γ to V_2: -0.68 -0.66 -0.61 -0.60 -0.50 -0.49 -0.35 -0.17 2.90 2.96 3.30 3.32 3.33 3.38 3.45 3.50
0.6 of the way from Γ to V_2: -0.77 -0.74 -0.69 -0.66 -0.54 -0.44 -0.34 -0.18 3.00 3.11 3.35 3.38 3.45 3.48 3.53 3.57
0.8 of the way from Γ to V_2: -0.78 -0.76 -0.73 -0.70 -0.60 -0.52 -0.41 -0.06 3.09 3.23 3.34 3.40 3.49 3.53 3.55 3.59
The bands nearest the valence top, in eV from it, for the down spin:
Γ: -0.79 -0.75 -0.72 -0.68 -0.68 -0.59 -0.59 -0.53 0.49 0.51 0.53 0.54 0.78 1.09 2.66 2.68
X: -0.88 -0.87 -0.84 -0.83 -0.81 -0.80 -0.77 -0.70 0.49 0.51 0.53 0.55 0.81 1.06 3.22 3.23
Y: -0.77 -0.76 -0.72 -0.68 -0.67 -0.59 -0.59 -0.53 0.49 0.51 0.53 0.54 0.78 1.09 2.66 2.68
Z: -0.76 -0.76 -0.73 -0.72 -0.61 -0.58 -0.57 -0.56 0.39 0.41 0.71 0.71 0.86 0.87 2.79 2.97
R_2: -0.88 -0.87 -0.85 -0.84 -0.80 -0.78 -0.76 -0.74 0.38 0.41 0.72 0.73 0.85 0.86 2.97 3.04
T_2: -0.76 -0.75 -0.75 -0.72 -0.61 -0.58 -0.57 -0.56 0.39 0.41 0.71 0.71 0.86 0.87 2.79 2.97
U_2: -0.88 -0.85 -0.85 -0.83 -0.81 -0.78 -0.76 -0.74 0.38 0.41 0.72 0.73 0.85 0.86 2.97 3.04
V_2: -0.88 -0.86 -0.85 -0.83 -0.81 -0.79 -0.77 -0.70 0.49 0.51 0.53 0.55 0.81 1.06 3.22 3.23
0.2 of the way from Γ to X: -0.80 -0.79 -0.75 -0.64 -0.63 -0.61 -0.59 -0.56 0.42 0.46 0.62 0.63 0.77 1.05 2.75 2.78
0.4 of the way from Γ to X: -0.88 -0.87 -0.79 -0.70 -0.68 -0.66 -0.61 -0.60 0.39 0.41 0.70 0.73 0.79 0.94 2.90 2.96
0.6 of the way from Γ to X: -0.88 -0.87 -0.82 -0.80 -0.78 -0.76 -0.69 -0.66 0.39 0.42 0.67 0.76 0.79 0.93 3.00 3.11
0.8 of the way from Γ to X: -0.88 -0.86 -0.85 -0.82 -0.82 -0.77 -0.74 -0.72 0.42 0.47 0.60 0.64 0.80 1.03 3.09 3.23
0.2 of the way from Y to Γ: -0.77 -0.76 -0.72 -0.68 -0.67 -0.59 -0.59 -0.53 0.49 0.51 0.53 0.54 0.78 1.09 2.66 2.68
0.4 of the way from Y to Γ: -0.78 -0.75 -0.72 -0.68 -0.67 -0.59 -0.59 -0.53 0.49 0.51 0.53 0.54 0.78 1.09 2.66 2.68
0.6 of the way from Y to Γ: -0.78 -0.75 -0.72 -0.68 -0.68 -0.59 -0.59 -0.53 0.49 0.51 0.53 0.54 0.78 1.09 2.66 2.68
0.8 of the way from Y to Γ: -0.78 -0.75 -0.72 -0.68 -0.68 -0.59 -0.59 -0.53 0.49 0.51 0.53 0.54 0.78 1.09 2.66 2.68
0.2 of the way from Γ to Z: -0.78 -0.75 -0.72 -0.69 -0.66 -0.60 -0.58 -0.53 0.45 0.50 0.56 0.57 0.78 1.08 2.65 2.71
0.4 of the way from Γ to Z: -0.78 -0.75 -0.72 -0.70 -0.65 -0.60 -0.57 -0.54 0.42 0.47 0.61 0.63 0.77 1.05 2.67 2.76
0.6 of the way from Γ to Z: -0.78 -0.75 -0.73 -0.71 -0.63 -0.59 -0.57 -0.55 0.40 0.44 0.65 0.71 0.76 1.00 2.71 2.84
0.8 of the way from Γ to Z: -0.77 -0.75 -0.73 -0.72 -0.62 -0.58 -0.57 -0.55 0.39 0.42 0.68 0.73 0.79 0.94 2.76 2.91
0.2 of the way from R_2 to Γ: -0.88 -0.86 -0.84 -0.83 -0.82 -0.80 -0.77 -0.69 0.42 0.45 0.62 0.64 0.79 1.03 2.93 3.14
0.4 of the way from R_2 to Γ: -0.88 -0.85 -0.82 -0.81 -0.77 -0.76 -0.73 -0.62 0.46 0.52 0.55 0.57 0.80 1.06 2.92 3.24
0.6 of the way from R_2 to Γ: -0.87 -0.86 -0.79 -0.74 -0.66 -0.65 -0.62 -0.57 0.39 0.43 0.67 0.76 0.79 0.93 2.88 3.05
0.8 of the way from R_2 to Γ: -0.81 -0.79 -0.75 -0.66 -0.63 -0.62 -0.58 -0.56 0.40 0.43 0.66 0.71 0.75 1.00 2.75 2.80
0.2 of the way from Γ to T_2: -0.78 -0.75 -0.72 -0.69 -0.66 -0.60 -0.58 -0.53 0.45 0.50 0.56 0.57 0.78 1.08 2.65 2.71
0.4 of the way from Γ to T_2: -0.78 -0.75 -0.72 -0.70 -0.65 -0.60 -0.57 -0.54 0.42 0.47 0.61 0.63 0.77 1.05 2.67 2.76
0.6 of the way from Γ to T_2: -0.78 -0.75 -0.73 -0.71 -0.63 -0.59 -0.57 -0.54 0.40 0.44 0.65 0.71 0.76 1.00 2.71 2.84
0.8 of the way from Γ to T_2: -0.77 -0.76 -0.74 -0.72 -0.62 -0.58 -0.57 -0.55 0.39 0.42 0.68 0.73 0.79 0.94 2.76 2.91
0.2 of the way from U_2 to Γ: -0.87 -0.86 -0.84 -0.83 -0.82 -0.81 -0.77 -0.69 0.42 0.45 0.62 0.64 0.79 1.03 2.93 3.14
0.4 of the way from U_2 to Γ: -0.88 -0.85 -0.81 -0.81 -0.77 -0.75 -0.73 -0.62 0.46 0.52 0.55 0.57 0.80 1.06 2.92 3.24
0.6 of the way from U_2 to Γ: -0.88 -0.86 -0.79 -0.74 -0.66 -0.65 -0.62 -0.57 0.39 0.43 0.67 0.76 0.79 0.93 2.88 3.05
0.8 of the way from U_2 to Γ: -0.81 -0.79 -0.75 -0.66 -0.63 -0.62 -0.58 -0.56 0.40 0.43 0.66 0.71 0.75 1.00 2.75 2.80
0.2 of the way from Γ to V_2: -0.81 -0.79 -0.75 -0.64 -0.63 -0.61 -0.59 -0.56 0.42 0.46 0.62 0.63 0.77 1.05 2.75 2.78
0.4 of the way from Γ to V_2: -0.89 -0.86 -0.79 -0.70 -0.68 -0.66 -0.61 -0.60 0.39 0.41 0.70 0.73 0.79 0.94 2.90 2.96
0.6 of the way from Γ to V_2: -0.89 -0.86 -0.83 -0.80 -0.78 -0.76 -0.69 -0.66 0.39 0.43 0.67 0.76 0.79 0.93 3.00 3.11
0.8 of the way from Γ to V_2: -0.88 -0.86 -0.84 -0.83 -0.81 -0.76 -0.73 -0.72 0.42 0.47 0.60 0.64 0.80 1.03 3.09 3.23
The density of states per eV and atom, smeared by 0.1 eV, against the energy in eV from the valence top. An orbital's share counts only what lies in the atoms' spheres. Energies with no states are left out. Columns: total, B s, B p, Cu d, Br s, Br p, Br d, Pb s, Pb p, up, down.
-7.8: 0.10 0.00 0.00 0.00 0.00 0.01 0.00 0.05 0.00 0.05 0.05
-7.6: 0.44 0.01 0.00 0.00 0.01 0.04 0.00 0.24 0.00 0.22 0.22
-7.4: 0.33 0.02 0.00 0.00 0.02 0.04 0.00 0.15 0.00 0.17 0.17
-7.2: 0.68 0.13 0.00 0.00 0.07 0.19 0.01 0.07 0.00 0.34 0.34
-7.0: 0.42 0.08 0.00 0.00 0.05 0.11 0.00 0.06 0.00 0.21 0.21
-6.8: 0.02 0.00 0.00 0.00 0.00 0.00 0.00 0.00 0.00 0.01 0.01
-5.6: 0.05 0.00 0.00 0.00 0.00 0.02 0.00 0.00 0.00 0.04 0.00
-5.4: 0.12 0.00 0.00 0.01 0.00 0.05 0.00 0.00 0.00 0.07 0.06
-5.2: 0.19 0.00 0.00 0.02 0.00 0.07 0.00 0.00 0.00 0.12 0.07
-5.0: 0.70 0.00 0.06 0.07 0.01 0.29 0.01 0.00 0.00 0.40 0.30
-4.8: 1.46 0.00 0.15 0.18 0.03 0.61 0.01 0.00 0.00 0.83 0.63
-4.6: 0.83 0.00 0.08 0.11 0.02 0.34 0.01 0.00 0.00 0.47 0.36
-4.4: 0.18 0.00 0.01 0.04 0.00 0.07 0.00 0.00 0.00 0.10 0.08
-4.2: 0.27 0.00 0.01 0.04 0.00 0.11 0.00 0.00 0.00 0.15 0.12
-4.0: 0.51 0.00 0.02 0.06 0.00 0.21 0.00 0.00 0.00 0.23 0.28
-3.8: 0.62 0.00 0.02 0.08 0.00 0.25 0.00 0.00 0.00 0.29 0.32
-3.6: 0.60 0.00 0.01 0.12 0.00 0.23 0.00 0.00 0.01 0.30 0.30
-3.4: 1.04 0.00 0.02 0.22 0.00 0.38 0.00 0.00 0.02 0.51 0.53
-3.2: 0.87 0.00 0.01 0.23 0.00 0.30 0.00 0.00 0.02 0.42 0.46
-3.0: 0.87 0.00 0.01 0.26 0.00 0.29 0.00 0.00 0.02 0.41 0.46
-2.8: 1.08 0.00 0.01 0.33 0.00 0.36 0.00 0.00 0.03 0.56 0.52
-2.6: 1.24 0.00 0.00 0.44 0.00 0.40 0.00 0.00 0.02 0.67 0.57
-2.4: 1.55 0.00 0.00 0.51 0.00 0.55 0.00 0.00 0.02 0.90 0.65
-2.2: 1.56 0.00 0.01 0.39 0.00 0.65 0.00 0.00 0.01 0.74 0.82
-2.0: 1.78 0.00 0.01 0.34 0.00 0.83 0.00 0.00 0.01 0.80 0.98
-1.8: 1.90 0.00 0.01 0.27 0.00 0.97 0.00 0.01 0.01 0.89 1.01
-1.6: 1.64 0.00 0.00 0.14 0.00 0.92 0.00 0.01 0.01 0.78 0.86
-1.4: 1.09 0.00 0.00 0.13 0.00 0.59 0.00 0.01 0.00 0.54 0.55
-1.2: 1.29 0.00 0.00 0.15 0.00 0.72 0.00 0.01 0.00 0.70 0.59
-1.0: 1.25 0.00 0.00 0.14 0.00 0.70 0.00 0.02 0.00 0.56 0.69
-0.8: 0.97 0.00 0.00 0.12 0.00 0.52 0.00 0.05 0.01 0.43 0.54
-0.6: 0.58 0.00 0.00 0.05 0.00 0.31 0.00 0.05 0.00 0.35 0.22
-0.4: 0.16 0.00 0.00 0.03 0.00 0.09 0.00 0.01 0.00 0.14 0.02
-0.2: 0.05 0.00 0.00 0.01 0.00 0.03 0.00 0.00 0.00 0.05 0.00
0.0: 0.04 0.00 0.00 0.01 0.00 0.02 0.00 0.00 0.00 0.04 0.00
0.2: 0.01 0.00 0.00 0.01 0.00 0.00 0.00 0.00 0.00 0.00 0.01
0.4: 0.13 0.00 0.00 0.07 0.00 0.04 0.00 0.00 0.00 0.00 0.13
0.6: 0.15 0.00 0.00 0.07 0.00 0.05 0.00 0.00 0.00 0.00 0.15
0.8: 0.13 0.00 0.00 0.06 0.00 0.05 0.00 0.00 0.00 0.00 0.13
1.0: 0.06 0.00 0.00 0.03 0.00 0.03 0.00 0.00 0.00 0.00 0.06
1.2: 0.01 0.00 0.00 0.01 0.00 0.01 0.00 0.00 0.00 0.00 0.01
2.6: 0.02 0.00 0.00 0.00 0.00 0.00 0.00 0.00 0.01 0.01 0.01
2.8: 0.10 0.00 0.00 0.00 0.00 0.01 0.00 0.00 0.03 0.05 0.05
3.0: 0.16 0.00 0.01 0.00 0.00 0.02 0.01 0.00 0.04 0.08 0.08
3.2: 0.34 0.00 0.06 0.00 0.01 0.04 0.01 0.00 0.04 0.17 0.17
3.4: 0.49 0.00 0.11 0.00 0.01 0.07 0.02 0.00 0.04 0.25 0.25
3.6: 0.40 0.00 0.08 0.00 0.01 0.06 0.02 0.00 0.04 0.20 0.20
3.8: 0.20 0.00 0.01 0.00 0.01 0.03 0.01 0.00 0.05 0.10 0.10
4.0: 0.42 0.00 0.01 0.00 0.01 0.06 0.01 0.00 0.12 0.21 0.21
4.2: 0.52 0.00 0.01 0.00 0.01 0.08 0.01 0.00 0.15 0.26 0.26
4.4: 0.31 0.00 0.00 0.00 0.01 0.05 0.01 0.00 0.09 0.16 0.15
4.6: 0.43 0.00 0.00 0.00 0.01 0.06 0.02 0.00 0.11 0.23 0.20
4.8: 0.34 0.00 0.00 0.00 0.01 0.05 0.01 0.00 0.07 0.17 0.18
5.0: 0.44 0.01 0.00 0.00 0.01 0.07 0.02 0.00 0.09 0.22 0.22
5.2: 0.59 0.05 0.00 0.00 0.02 0.11 0.03 0.00 0.09 0.30 0.29
5.4: 0.59 0.06 0.00 0.00 0.02 0.11 0.04 0.00 0.03 0.31 0.28
5.6: 0.47 0.05 0.00 0.00 0.02 0.09 0.03 0.00 0.01 0.22 0.25
5.8: 0.31 0.01 0.00 0.00 0.01 0.05 0.02 0.00 0.00 0.15 0.15
6.0: 0.30 0.00 0.00 0.00 0.01 0.04 0.02 0.00 0.00 0.14 0.16
6.2: 0.15 0.00 0.00 0.00 0.01 0.02 0.01 0.00 0.00 0.07 0.09
6.4: 0.30 0.00 0.02 0.00 0.01 0.03 0.03 0.00 0.00 0.16 0.15
6.6: 0.54 0.01 0.04 0.00 0.02 0.05 0.05 0.00 0.00 0.27 0.27
6.8: 0.56 0.00 0.06 0.00 0.02 0.05 0.06 0.00 0.01 0.28 0.28
7.0: 0.62 0.00 0.07 0.00 0.02 0.06 0.07 0.00 0.01 0.31 0.31
7.2: 0.55 0.00 0.06 0.00 0.02 0.05 0.06 0.00 0.01 0.27 0.28
7.4: 0.52 0.00 0.06 0.00 0.01 0.05 0.06 0.00 0.01 0.26 0.26
7.6: 0.52 0.00 0.04 0.00 0.01 0.05 0.05 0.00 0.01 0.27 0.25
7.8: 0.58 0.00 0.02 0.00 0.01 0.05 0.06 0.00 0.00 0.30 0.28
8.0: 0.72 0.00 0.02 0.01 0.02 0.06 0.07 0.00 0.01 0.36 0.35
8.2: 0.73 0.00 0.02 0.01 0.01 0.05 0.07 0.00 0.01 0.37 0.36
8.4: 0.85 0.00 0.02 0.01 0.02 0.06 0.09 0.00 0.01 0.43 0.42
8.6: 0.81 0.00 0.02 0.01 0.01 0.06 0.09 0.00 0.01 0.40 0.41
8.8: 0.72 0.00 0.01 0.01 0.01 0.06 0.08 0.00 0.01 0.36 0.36
9.0: 0.76 0.00 0.01 0.01 0.01 0.06 0.09 0.00 0.01 0.38 0.38
9.2: 0.78 0.00 0.01 0.01 0.01 0.06 0.09 0.00 0.01 0.39 0.39
9.4: 0.80 0.00 0.01 0.01 0.01 0.06 0.10 0.00 0.01 0.40 0.40
9.6: 0.82 0.00 0.01 0.01 0.01 0.06 0.10 0.00 0.01 0.42 0.40
9.8: 0.90 0.00 0.01 0.01 0.01 0.07 0.12 0.00 0.01 0.45 0.45

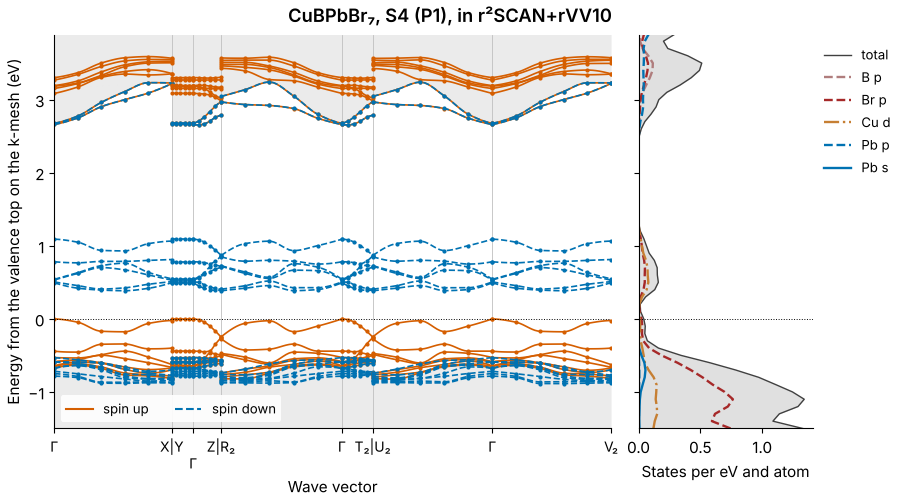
Bands and density of states of S4, in its cell of 60 atoms. The gap is 0.38 eV and indirect. The valence top lies at Γ with most weight on Br p, and the conduction bottom at k = (0.50, 0.50, 0.00) in the calculated cell's axes with most on Cu d. Dots are calculated levels and lines join them in order of energy; only 16 bands round the valence top were kept for each spin, and any others lie in the grey areas.

S41, an ordered state, has 20 atoms in the cell that was calculated.
Relaxed:
P1; a 4.216, b 6.100, c 23.749, α 84.0, β 87.4, γ 84.8
Cu 0.480 0.545 0.493
Cu 0.982 0.044 0.493
B 0.780 0.435 0.731
B 0.172 0.729 0.254
Pb 0.632 0.631 0.924
Pb 0.104 0.077 0.061
Br 0.071 0.643 0.182
Br 0.024 0.010 0.276
Br 0.422 0.523 0.303
Br 0.571 0.174 0.137
Br 0.401 0.883 0.431
Br 0.051 0.268 0.682
Br 0.651 0.293 0.803
Br 0.642 0.734 0.708
Br 0.609 0.086 0.959
Br 0.094 0.560 0.026
Br 0.557 0.203 0.554
Br 0.902 0.383 0.432
Br 0.065 0.707 0.555
Br 0.131 0.787 0.848
Cu has 4 Br at 2.41–2.45 Å; B has 3 Br at 1.89–1.91 Å; Pb has 6 Br at 2.87–3.35 Å.
By those neighbours, the Cu polyhedra share edges with one another and form chains; no two B share an anion; the Pb polyhedra share corners and edges with one another and form sheets. All the bonds between cations and anions together form isolated groups, chains and sheets.
Volume 30.23 Å³/atom. Energy +3.5 meV/atom above DFT's lowest, where the learned potential had +4.0 above its own lowest of these.
On the final k-mesh, 6×4×1, the largest force is 0.008 eV/Å.
The gap is 0.46 eV, and the smallest direct one 0.92 eV.
The valence top lies at Γ in the up spin, and is 68% Br p and 31% Cu d. Its inverse masses along x, y and z are 0.85, 2.15 and 0.00 per electron mass.
The conduction bottom lies at X in the down spin, and is 61% Cu d and 37% Br p. Its inverse masses along x, y and z are 0.32, 0.74 and 0.01 per electron mass.
The net moment's size is 2.00 μB for the 20 atoms, with Cu 0.46 and Br 0.00 to 0.20 in the atoms' spheres.
The relaxation and the bands in r²SCAN+rVV10 took 14877 s on 16 CPU cores (Intel(R) Xeon(R) Processor).

S417, an ordered state, has 20 atoms in the cell that was calculated.
Relaxed:
P1; a 4.105, b 7.001, c 21.496, α 99.3, β 93.3, γ 90.3
Cu 0.945 0.255 0.853
Cu 0.536 0.726 0.149
B 0.530 0.852 0.594
B 0.159 0.242 0.410
Pb 0.526 0.721 0.842
Pb 0.950 0.193 0.138
Br 0.074 0.330 0.495
Br 0.640 0.832 0.509
Br 0.994 0.425 0.765
Br 0.492 0.025 0.223
Br 0.565 0.632 0.636
Br 0.350 0.414 0.361
Br 0.384 0.090 0.639
Br 0.058 0.982 0.372
Br 0.031 0.554 0.928
Br 0.443 0.426 0.077
Br 0.632 0.109 0.924
Br 0.433 0.896 0.061
Br 0.001 0.954 0.781
Br 0.897 0.583 0.220
Cu has 4 Br at 2.40–2.43 Å; B has 3 Br at 1.89–1.91 Å; Pb has 7 Br at 3.00–3.21 Å.
By those neighbours, no two Cu share an anion; no two B share an anion; the Pb polyhedra share faces with one another and form chains. All the bonds between cations and anions together form isolated groups and sheets.
Volume 30.43 Å³/atom. Energy +10.5 meV/atom above DFT's lowest, where the learned potential had +14.4 above its own lowest of these.
On the final k-mesh, 6×4×1, the largest force is 0.015 eV/Å.
The gap is 0.53 eV, and the smallest direct one 0.81 eV.
The valence top lies at 0.5 of the way from Y to Γ in the up spin, and is 69% Br p and 28% Cu d. Its inverse masses along x, y and z are 0.15, 0.92 and 0.02 per electron mass.
The conduction bottom lies at X in the down spin, and is 60% Cu d and 36% Br p. Its inverse masses along x, y and z are 0.17, 0.97 and 0.14 per electron mass.
The net moment's size is 2.00 μB for the 20 atoms, with Cu 0.45 and Br 0.00 to 0.11 in the atoms' spheres.
The relaxation and the bands in r²SCAN+rVV10 took 4172 s on 16 CPU cores (Intel(R) Xeon(R) Processor).

S5, an ordered state, has 60 atoms in the cell that was calculated.
Its relaxation, from the learned potential's structure, with the volume in Å³/atom, the pressure in GPa, the largest force in eV/Å and the energy in meV/atom above the last step's:
30.469 +0.57 0.203 +1.27
31.082 +0.28 0.202 +1.06
30.887 +0.07 0.040 +0.06
30.922 -0.01 0.050 +0.03
31.011 -0.05 0.013 0.00
Relaxed:
P1; a 4.263, b 18.614, c 24.113, α 103.1, β 91.8, γ 92.4
Cu 0.646 0.871 0.504
Cu 0.309 0.037 0.502
Cu 0.964 0.203 0.500
Cu 0.638 0.371 0.502
Cu 0.310 0.538 0.504
Cu 0.990 0.707 0.506
B 0.724 0.377 0.261
B 0.190 0.226 0.747
B 0.761 0.717 0.263
B 0.390 0.561 0.748
B 0.758 0.046 0.257
B 0.112 0.894 0.744
Pb 0.826 0.087 0.072
Pb 0.311 0.524 0.937
Pb 0.816 0.421 0.075
Pb 0.310 0.856 0.934
Pb 0.822 0.753 0.072
Pb 0.319 0.189 0.934
Br 0.312 0.285 0.820
Br 0.297 0.127 0.724
Br 0.871 0.942 0.696
Br 0.788 0.459 0.862
Br 0.968 0.118 0.562
Br 0.889 0.147 0.283
Br 0.842 0.325 0.188
Br 0.521 0.997 0.304
Br 0.350 0.151 0.147
Br 0.845 0.229 0.035
Br 0.642 0.954 0.441
Br 0.324 0.956 0.567
Br 0.292 0.120 0.438
Br 0.293 0.382 0.973
Br 0.275 0.619 0.819
Br 0.288 0.459 0.727
Br 0.960 0.271 0.696
Br 0.787 0.792 0.858
Br 0.304 0.451 0.564
Br 0.844 0.478 0.289
Br 0.858 0.659 0.190
Br 0.485 0.325 0.306
Br 0.340 0.486 0.150
Br 0.837 0.563 0.038
Br 0.967 0.289 0.439
Br 0.618 0.283 0.561
Br 0.660 0.460 0.444
Br 0.295 0.715 0.971
Br 0.269 0.951 0.816
Br 0.197 0.793 0.719
Br 0.606 0.609 0.697
Br 0.796 0.124 0.859
Br 0.642 0.786 0.566
Br 0.893 0.818 0.286
Br 0.861 0.991 0.184
Br 0.529 0.671 0.313
Br 0.346 0.817 0.148
Br 0.838 0.894 0.035
Br 0.306 0.623 0.442
Br 0.993 0.622 0.568
Br 0.999 0.792 0.445
Br 0.302 0.047 0.970
Cu has 4 Br at 2.40–2.42 Å; B has 3 Br at 1.89–1.91 Å; Pb has 5 Br at 2.87–3.20 Å.
By those neighbours, the Cu polyhedra share edges with one another and form chains; no two B share an anion; the Pb polyhedra share edges with one another and form chains. All the bonds between cations and anions together form isolated groups and chains.

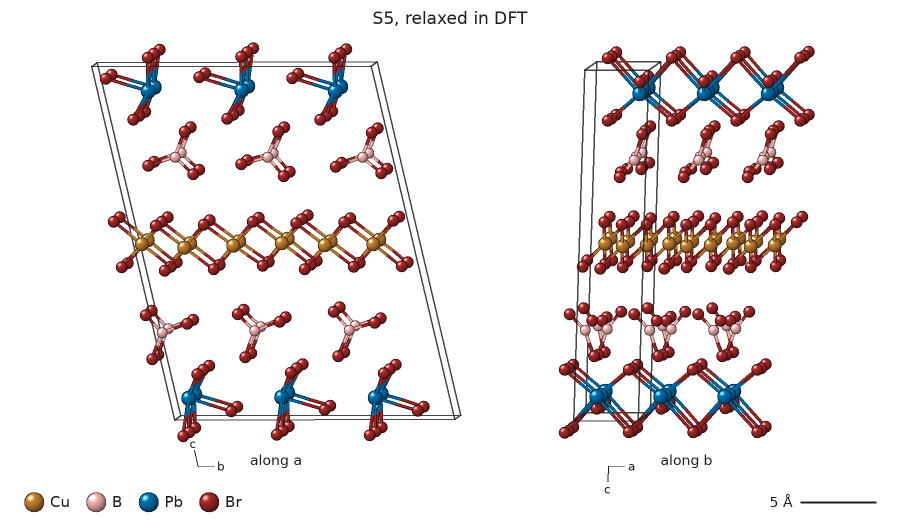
S5, relaxed in DFT, seen along a (left) and along b (right), with its conventional cell outlined.

Volume 31.01 Å³/atom. Energy +1.6 meV/atom above DFT's lowest, where the learned potential had +1.9 above its own lowest of these.
On the final k-mesh, 6×2×1, the largest force is 0.015 eV/Å.
The gap is 0.38 eV, and the smallest direct one 0.94 eV.
The valence top lies at k = (0.000, 0.000, 0.000) in the calculated cell's axes in the up spin, and is 70% Br p and 30% Cu d. Its inverse masses along x, y and z are 0.66, 2.57 and 0.00 per electron mass.
The conduction bottom lies at k = (0.500, 0.500, 0.000) in the calculated cell's axes in the down spin, and is 62% Cu d and 36% Br p. Its inverse masses along x, y and z are 0.21, 0.79 and -0.01 per electron mass.
The net moment's size is 6.00 μB for the 60 atoms, with Cu 0.46 and Br 0.00 to 0.21 in the atoms' spheres.
The relaxation and the bands in r²SCAN+rVV10 took 24114 s on 16 CPU cores (Intel(R) Xeon(R) Processor).
The density of states per eV and atom, smeared by 0.1 eV, against the energy in eV from the valence top. An orbital's share counts only what lies in the atoms' spheres. Energies with no states are left out. Columns: total, B s, B p, Cu d, Br s, Br p, Br d, Pb s, Pb p, up, down.
-7.8: 0.09 0.00 0.00 0.00 0.00 0.01 0.00 0.05 0.00 0.04 0.04
-7.6: 0.44 0.01 0.00 0.00 0.01 0.04 0.00 0.24 0.00 0.22 0.22
-7.4: 0.34 0.02 0.00 0.00 0.02 0.04 0.00 0.15 0.00 0.17 0.17
-7.2: 0.67 0.13 0.00 0.00 0.07 0.19 0.01 0.07 0.00 0.34 0.33
-7.0: 0.44 0.08 0.00 0.00 0.05 0.12 0.00 0.06 0.00 0.22 0.22
-6.8: 0.02 0.00 0.00 0.00 0.00 0.00 0.00 0.01 0.00 0.01 0.01
-5.6: 0.04 0.00 0.00 0.00 0.00 0.02 0.00 0.00 0.00 0.04 0.00
-5.4: 0.12 0.00 0.00 0.01 0.00 0.05 0.00 0.00 0.00 0.07 0.06
-5.2: 0.19 0.00 0.00 0.02 0.00 0.07 0.00 0.00 0.00 0.12 0.07
-5.0: 0.68 0.00 0.06 0.07 0.01 0.28 0.00 0.00 0.00 0.38 0.29
-4.8: 1.47 0.00 0.15 0.19 0.03 0.61 0.01 0.00 0.00 0.84 0.63
-4.6: 0.84 0.00 0.08 0.11 0.02 0.35 0.01 0.00 0.00 0.48 0.36
-4.4: 0.19 0.00 0.01 0.04 0.00 0.07 0.00 0.00 0.00 0.11 0.08
-4.2: 0.28 0.00 0.01 0.04 0.00 0.11 0.00 0.00 0.00 0.15 0.13
-4.0: 0.51 0.00 0.02 0.06 0.00 0.21 0.00 0.00 0.00 0.23 0.28
-3.8: 0.61 0.00 0.02 0.08 0.00 0.24 0.00 0.00 0.00 0.29 0.32
-3.6: 0.60 0.00 0.01 0.12 0.00 0.23 0.00 0.00 0.01 0.30 0.30
-3.4: 1.03 0.00 0.02 0.22 0.00 0.38 0.00 0.00 0.02 0.50 0.53
-3.2: 0.88 0.00 0.01 0.22 0.00 0.30 0.00 0.00 0.02 0.42 0.46
-3.0: 0.86 0.00 0.01 0.26 0.00 0.29 0.00 0.00 0.02 0.40 0.46
-2.8: 1.09 0.00 0.01 0.33 0.00 0.37 0.00 0.00 0.03 0.57 0.53
-2.6: 1.25 0.00 0.00 0.44 0.00 0.41 0.00 0.00 0.02 0.67 0.58
-2.4: 1.54 0.00 0.00 0.51 0.00 0.54 0.00 0.00 0.02 0.90 0.64
-2.2: 1.55 0.00 0.01 0.39 0.00 0.64 0.00 0.00 0.01 0.74 0.81
-2.0: 1.74 0.00 0.01 0.34 0.00 0.80 0.00 0.00 0.01 0.78 0.96
-1.8: 1.89 0.00 0.01 0.27 0.00 0.97 0.00 0.01 0.01 0.88 1.01
-1.6: 1.65 0.00 0.00 0.14 0.00 0.92 0.00 0.01 0.01 0.78 0.87
-1.4: 1.10 0.00 0.00 0.13 0.00 0.60 0.00 0.01 0.00 0.54 0.55
-1.2: 1.28 0.00 0.00 0.15 0.00 0.72 0.00 0.01 0.00 0.70 0.58
-1.0: 1.24 0.00 0.00 0.15 0.00 0.69 0.00 0.02 0.00 0.56 0.68
-0.8: 0.98 0.00 0.00 0.12 0.00 0.53 0.00 0.05 0.01 0.43 0.55
-0.6: 0.60 0.00 0.00 0.05 0.00 0.33 0.00 0.05 0.00 0.37 0.24
-0.4: 0.18 0.00 0.00 0.03 0.00 0.10 0.00 0.01 0.00 0.15 0.03
-0.2: 0.05 0.00 0.00 0.01 0.00 0.03 0.00 0.00 0.00 0.05 0.00
0.0: 0.04 0.00 0.00 0.01 0.00 0.02 0.00 0.00 0.00 0.04 0.00
0.2: 0.01 0.00 0.00 0.01 0.00 0.00 0.00 0.00 0.00 0.00 0.01
0.4: 0.13 0.00 0.00 0.07 0.00 0.04 0.00 0.00 0.00 0.00 0.13
0.6: 0.15 0.00 0.00 0.07 0.00 0.05 0.00 0.00 0.00 0.00 0.15
0.8: 0.13 0.00 0.00 0.06 0.00 0.05 0.00 0.00 0.00 0.00 0.13
1.0: 0.06 0.00 0.00 0.03 0.00 0.03 0.00 0.00 0.00 0.00 0.06
1.2: 0.01 0.00 0.00 0.01 0.00 0.01 0.00 0.00 0.00 0.00 0.01
2.6: 0.02 0.00 0.00 0.00 0.00 0.00 0.00 0.00 0.01 0.01 0.01
2.8: 0.10 0.00 0.00 0.00 0.00 0.01 0.00 0.00 0.03 0.05 0.05
3.0: 0.16 0.00 0.02 0.00 0.00 0.02 0.01 0.00 0.04 0.08 0.08
3.2: 0.33 0.00 0.06 0.00 0.01 0.04 0.01 0.00 0.04 0.16 0.16
3.4: 0.48 0.00 0.11 0.00 0.01 0.07 0.02 0.00 0.04 0.24 0.24
3.6: 0.40 0.00 0.08 0.00 0.01 0.06 0.02 0.00 0.04 0.20 0.20
3.8: 0.20 0.00 0.01 0.00 0.01 0.03 0.01 0.00 0.05 0.10 0.10
4.0: 0.41 0.00 0.01 0.00 0.01 0.06 0.01 0.00 0.12 0.20 0.20
4.2: 0.53 0.00 0.01 0.00 0.01 0.08 0.01 0.00 0.16 0.27 0.26
4.4: 0.31 0.00 0.00 0.00 0.01 0.05 0.01 0.00 0.08 0.16 0.14
4.6: 0.43 0.00 0.00 0.00 0.01 0.06 0.02 0.00 0.11 0.23 0.20
4.8: 0.35 0.00 0.00 0.00 0.01 0.05 0.02 0.00 0.08 0.17 0.18
5.0: 0.46 0.02 0.00 0.00 0.01 0.08 0.02 0.00 0.09 0.23 0.23
5.2: 0.58 0.04 0.00 0.00 0.02 0.11 0.03 0.00 0.09 0.29 0.29
5.4: 0.56 0.06 0.00 0.00 0.02 0.11 0.04 0.00 0.04 0.30 0.26
5.6: 0.47 0.05 0.00 0.00 0.02 0.10 0.04 0.00 0.01 0.22 0.25
5.8: 0.31 0.02 0.00 0.00 0.01 0.05 0.02 0.00 0.00 0.16 0.15
6.0: 0.30 0.00 0.00 0.00 0.01 0.04 0.02 0.00 0.00 0.14 0.16
6.2: 0.15 0.00 0.00 0.00 0.01 0.02 0.01 0.00 0.00 0.07 0.09
6.4: 0.32 0.00 0.02 0.00 0.01 0.03 0.03 0.00 0.00 0.16 0.15
6.6: 0.52 0.01 0.05 0.00 0.02 0.05 0.05 0.00 0.00 0.26 0.26
6.8: 0.54 0.00 0.06 0.00 0.02 0.05 0.05 0.00 0.01 0.27 0.27
7.0: 0.58 0.00 0.06 0.00 0.02 0.05 0.06 0.00 0.01 0.29 0.29
7.2: 0.55 0.00 0.06 0.00 0.02 0.05 0.06 0.00 0.01 0.27 0.27

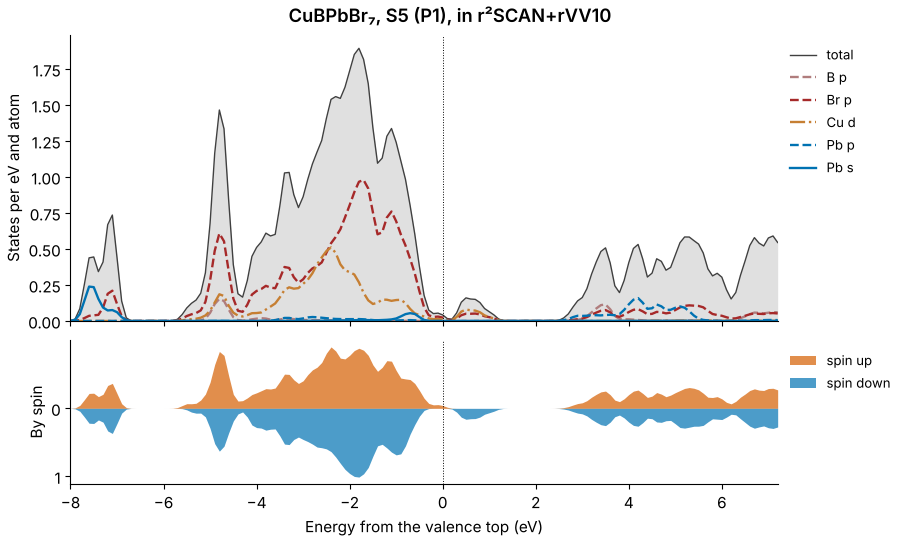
Density of states of S5, smeared by 0.1 eV. The gap on the k-mesh is 0.38 eV. The valence top has most weight on Br p, and the conduction bottom on Cu d. No bands along a path were calculated for this cell of 60 atoms.

S50, an ordered state, has 40 atoms in the cell that was calculated.
Relaxed:
P1; a 4.185, b 12.341, c 23.792, α 86.4, β 87.7, γ 83.4
Cu 0.960 0.204 0.994
Cu 0.460 0.454 0.995
Cu 0.953 0.703 0.996
Cu 0.461 0.954 0.995
B 0.629 0.349 0.243
B 0.328 0.239 0.758
B 0.978 0.854 0.228
B 0.316 0.737 0.760
Pb 0.661 0.140 0.433
Pb 0.254 0.397 0.568
Pb 0.705 0.642 0.435
Pb 0.217 0.899 0.569
Br 0.223 0.195 0.686
Br 0.184 0.380 0.782
Br 0.578 0.136 0.806
Br 0.722 0.454 0.643
Br 0.055 0.052 0.934
Br 0.706 0.352 0.321
Br 0.725 0.471 0.195
Br 0.458 0.229 0.214
Br 0.194 0.083 0.358
Br 0.783 0.405 0.466
Br 0.856 0.351 0.056
Br 0.370 0.107 0.054
Br 0.569 0.307 0.932
Br 0.136 0.135 0.536
Br 0.211 0.691 0.689
Br 0.167 0.878 0.784
Br 0.572 0.636 0.808
Br 0.686 0.949 0.645
Br 0.051 0.553 0.935
Br 0.145 0.717 0.201
Br 0.723 0.864 0.296
Br 0.063 0.985 0.186
Br 0.232 0.609 0.356
Br 0.738 0.904 0.466
Br 0.849 0.852 0.057
Br 0.351 0.602 0.057
Br 0.559 0.805 0.934
Br 0.180 0.634 0.537
Cu has 4 Br at 2.40–2.44 Å; B has 3 Br at 1.89–1.91 Å; Pb has 5 or 6 Br at 2.85–3.42 Å (uncounted ones from 3.46).
By those neighbours, the Cu polyhedra share edges with one another and form chains; no two B share an anion; the Pb polyhedra share corners and edges with one another and form chains. All the bonds between cations and anions together form isolated groups and chains.
Volume 30.44 Å³/atom. Energy +4.5 meV/atom above DFT's lowest, where the learned potential had +4.4 above its own lowest of these.
On the final k-mesh, 6×2×1, the largest force is 0.029 eV/Å.
The gap is 0.44 eV, and the smallest direct one 0.90 eV.
The valence top lies at k = (0.000, 0.000, 0.000) in the calculated cell's axes in the up spin, and is 69% Br p and 31% Cu d. Its inverse masses along x, y and z are 0.77, 2.29 and 0.00 per electron mass.
The conduction bottom lies at k = (0.000, 0.000, 0.000) in the calculated cell's axes in the down spin, and is 61% Cu d and 36% Br p. Its inverse masses along x, y and z are 0.20, 0.86 and 0.00 per electron mass.
The net moment's size is 4.00 μB for the 40 atoms, with Cu 0.46 and Br 0.00 to 0.21 in the atoms' spheres.
The relaxation and the bands in r²SCAN+rVV10 took 23454 s on 16 CPU cores (Intel(R) Xeon(R) Processor).

S6, an ordered state, has 20 atoms in the cell that was calculated.
Its relaxation, from the learned potential's structure, with the volume in Å³/atom, the pressure in GPa, the largest force in eV/Å and the energy in meV/atom above the last step's:
30.038 +0.57 0.204 +1.23
30.642 +0.36 0.205 +1.17
30.292 +0.01 0.026 +0.03
30.218 +0.01 0.014 0.00
Relaxed:
P1; a 4.204, b 6.126, c 23.842, α 97.1, β 92.7, γ 96.4
Cu 0.858 0.357 0.000
Cu 0.357 0.854 0.000
B 0.614 0.756 0.762
B 0.601 0.462 0.238
Pb 0.419 0.381 0.566
Pb 0.794 0.841 0.433
Br 0.743 0.382 0.309
Br 0.736 0.743 0.216
Br 0.321 0.250 0.188
Br 0.281 0.913 0.356
Br 0.793 0.069 0.061
Br 0.477 0.474 0.783
Br 0.474 0.838 0.691
Br 0.894 0.966 0.812
Br 0.933 0.309 0.643
Br 0.327 0.893 0.537
Br 0.930 0.635 0.937
Br 0.421 0.143 0.939
Br 0.284 0.577 0.062
Br 0.887 0.329 0.463
Cu has 4 Br at 2.41–2.44 Å; B has 3 Br at 1.89–1.91 Å; Pb has 6 Br at 2.85–3.35 Å.
By those neighbours, the Cu polyhedra share edges with one another and form chains; no two B share an anion; the Pb polyhedra share corners and edges with one another and form sheets. All the bonds between cations and anions together form isolated groups, chains and sheets.

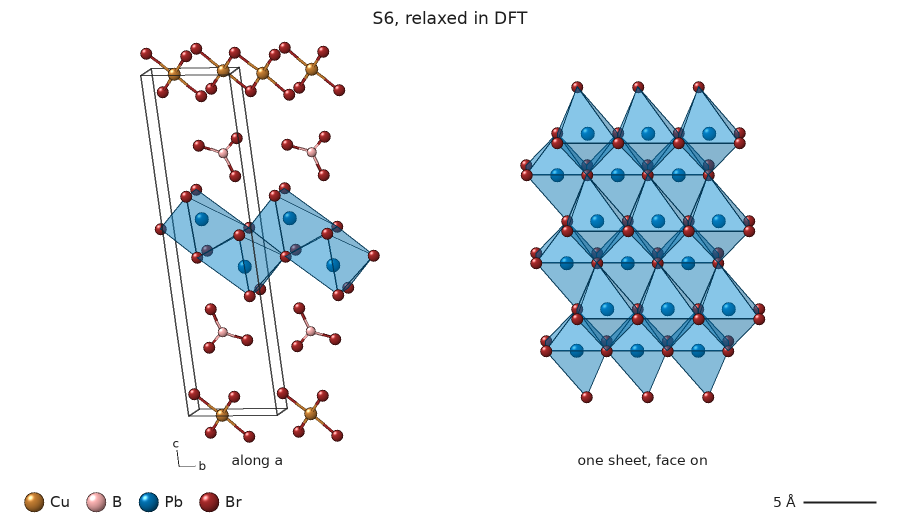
S6, relaxed in DFT, seen along a (left) and as one sheet, face on (right), with its conventional cell outlined. Polyhedra are drawn round Pb.

Volume 30.22 Å³/atom. Energy +1.7 meV/atom above DFT's lowest, where the learned potential had +2.0 above its own lowest of these.
On the final k-mesh, 6×4×1, the largest force is 0.035 eV/Å.
The gap is 0.44 eV, and the smallest direct one 0.99 eV.
The valence top lies at Γ in the up spin, and is 69% Br p and 31% Cu d. Its inverse masses along x, y and z are 0.80, 2.26 and 0.00 per electron mass.
The conduction bottom lies at X in the down spin, and is 61% Cu d and 37% Br p. Its inverse masses along x, y and z are 0.28, 0.87 and 0.00 per electron mass.
The net moment's size is 2.00 μB for the 20 atoms, with Cu 0.46 and Br 0.00 to 0.21 in the atoms' spheres.
The relaxation and the bands in r²SCAN+rVV10 took 3299 s on 16 CPU cores (Intel(R) Xeon(R) Processor).
The bands nearest the valence top, in eV from it, for the up spin:
Γ: -1.07 -1.01 -0.88 -0.82 -0.69 -0.49 -0.43 0.00 3.12 3.28 3.47 3.66 4.16 4.32 4.41 4.71
X: -1.39 -1.35 -1.16 -1.12 -1.10 -0.96 -0.72 -0.66 3.53 3.58 3.94 4.02 4.45 4.56 5.10 5.26
Y: -1.08 -1.01 -0.85 -0.82 -0.70 -0.47 -0.45 0.00 3.12 3.28 3.45 3.67 4.15 4.37 4.41 4.72
Z: -1.17 -1.08 -1.05 -1.00 -0.69 -0.66 -0.64 -0.55 2.65 2.88 3.21 3.39 3.70 4.03 4.65 4.84
R: -1.09 -0.96 -0.91 -0.78 -0.78 -0.65 -0.37 -0.06 2.81 3.04 3.53 3.58 4.02 4.02 4.59 4.73
T: -1.15 -1.11 -1.05 -1.00 -0.69 -0.68 -0.62 -0.55 2.65 2.88 3.22 3.39 3.70 4.03 4.65 4.84
U: -1.06 -0.98 -0.90 -0.79 -0.77 -0.65 -0.37 -0.06 2.81 3.04 3.55 3.56 4.02 4.02 4.60 4.71
V: -1.35 -1.35 -1.18 -1.14 -1.08 -0.98 -0.72 -0.66 3.53 3.59 3.95 4.01 4.45 4.56 5.10 5.26
0.5 of the way from Γ to X: -1.19 -1.09 -1.04 -0.99 -0.84 -0.72 -0.56 -0.43 3.44 3.52 3.92 4.22 4.28 4.54 4.83 5.03
0.5 of the way from Y to Γ: -1.08 -1.01 -0.87 -0.82 -0.69 -0.48 -0.44 0.00 3.12 3.28 3.46 3.67 4.15 4.35 4.41 4.71
0.5 of the way from Γ to Z: -1.07 -1.03 -0.96 -0.88 -0.71 -0.58 -0.51 -0.42 2.81 3.18 3.33 3.56 4.17 4.31 4.69 4.76
0.5 of the way from R to Γ: -1.14 -1.06 -1.03 -0.86 -0.69 -0.61 -0.41 -0.03 3.32 3.46 3.66 3.91 4.06 4.21 4.77 4.82
0.5 of the way from Γ to T: -1.08 -1.04 -0.95 -0.88 -0.72 -0.56 -0.53 -0.42 2.81 3.18 3.33 3.56 4.17 4.31 4.69 4.76
0.5 of the way from U to Γ: -1.10 -1.09 -1.03 -0.86 -0.69 -0.61 -0.41 -0.03 3.32 3.46 3.66 3.91 4.06 4.21 4.77 4.82
0.5 of the way from Γ to V: -1.18 -1.09 -1.04 -0.99 -0.85 -0.72 -0.56 -0.43 3.44 3.52 3.92 4.22 4.28 4.54 4.84 5.01
The bands nearest the valence top, in eV from it, for the down spin:
Γ: -1.15 -1.09 -1.04 -0.88 -0.68 -0.67 -0.50 -0.47 0.77 1.10 3.12 3.28 3.47 3.67 4.16 4.43
X: -1.54 -1.39 -1.34 -1.31 -1.12 -0.97 -0.82 -0.79 0.44 0.50 3.53 3.58 3.95 4.02 4.45 4.56
Y: -1.13 -1.09 -1.07 -0.84 -0.69 -0.66 -0.50 -0.47 0.77 1.10 3.12 3.28 3.45 3.67 4.15 4.49
Z: -1.08 -1.06 -1.02 -0.92 -0.84 -0.79 -0.65 -0.55 0.44 0.50 2.65 2.88 3.22 3.39 3.70 4.03
R: -1.19 -1.16 -0.97 -0.91 -0.78 -0.73 -0.65 -0.48 0.82 1.05 2.81 3.04 3.54 3.58 4.02 4.02
T: -1.07 -1.05 -1.02 -0.92 -0.84 -0.79 -0.65 -0.55 0.44 0.50 2.65 2.88 3.22 3.39 3.70 4.03
U: -1.19 -1.16 -0.97 -0.90 -0.78 -0.73 -0.65 -0.48 0.82 1.05 2.81 3.04 3.56 3.56 4.02 4.02
V: -1.55 -1.39 -1.35 -1.30 -1.12 -0.98 -0.82 -0.79 0.44 0.50 3.53 3.59 3.95 4.01 4.45 4.56
0.5 of the way from Γ to X: -1.18 -1.06 -1.04 -0.99 -0.92 -0.87 -0.81 -0.72 0.63 0.72 3.44 3.52 3.92 4.22 4.28 4.54
0.5 of the way from Y to Γ: -1.14 -1.09 -1.06 -0.85 -0.69 -0.67 -0.50 -0.47 0.77 1.10 3.12 3.28 3.46 3.67 4.15 4.46
0.5 of the way from Γ to Z: -1.14 -1.09 -1.02 -0.88 -0.71 -0.69 -0.63 -0.55 0.64 0.73 2.81 3.19 3.33 3.56 4.17 4.31
0.5 of the way from R to Γ: -1.13 -1.04 -1.03 -0.93 -0.89 -0.82 -0.67 -0.60 0.80 1.07 3.32 3.46 3.66 3.91 4.06 4.21
0.5 of the way from Γ to T: -1.13 -1.09 -1.05 -0.86 -0.72 -0.69 -0.63 -0.55 0.64 0.73 2.81 3.19 3.33 3.56 4.17 4.31
0.5 of the way from U to Γ: -1.12 -1.04 -1.02 -0.95 -0.89 -0.80 -0.68 -0.60 0.80 1.07 3.32 3.46 3.66 3.91 4.06 4.21
0.5 of the way from Γ to V: -1.17 -1.06 -1.04 -0.99 -0.92 -0.88 -0.81 -0.72 0.64 0.72 3.44 3.53 3.92 4.22 4.28 4.54
The density of states per eV and atom, smeared by 0.1 eV, against the energy in eV from the valence top. An orbital's share counts only what lies in the atoms' spheres. Energies with no states are left out. Columns: total, B s, B p, Cu s, Cu d, Br s, Br p, Br d, Pb s, Pb p, up, down.
-8.0: 0.02 0.00 0.00 0.00 0.00 0.00 0.00 0.00 0.01 0.00 0.01 0.01
-7.8: 0.25 0.00 0.00 0.00 0.00 0.01 0.02 0.00 0.14 0.00 0.12 0.12
-7.6: 0.41 0.00 0.00 0.00 0.00 0.01 0.03 0.00 0.23 0.00 0.20 0.20
-7.4: 0.22 0.01 0.00 0.00 0.00 0.01 0.02 0.00 0.12 0.00 0.11 0.11
-7.2: 0.52 0.10 0.00 0.00 0.00 0.06 0.15 0.01 0.05 0.00 0.26 0.26
-7.0: 0.55 0.12 0.00 0.00 0.00 0.06 0.17 0.01 0.03 0.00 0.27 0.28
-6.8: 0.03 0.01 0.00 0.00 0.00 0.00 0.01 0.00 0.00 0.00 0.02 0.02
-5.6: 0.01 0.00 0.00 0.00 0.00 0.00 0.00 0.00 0.00 0.00 0.01 0.00
-5.4: 0.08 0.00 0.00 0.01 0.01 0.00 0.03 0.00 0.00 0.00 0.06 0.02
-5.2: 0.16 0.00 0.00 0.02 0.02 0.00 0.06 0.00 0.00 0.00 0.08 0.07
-5.0: 0.49 0.00 0.04 0.02 0.04 0.01 0.21 0.00 0.00 0.00 0.31 0.19
-4.8: 1.24 0.00 0.13 0.02 0.12 0.02 0.53 0.01 0.00 0.00 0.65 0.58
-4.6: 1.15 0.00 0.11 0.02 0.17 0.02 0.47 0.01 0.00 0.00 0.68 0.47
-4.4: 0.33 0.00 0.02 0.01 0.06 0.01 0.13 0.00 0.00 0.00 0.18 0.15
-4.2: 0.23 0.00 0.01 0.00 0.04 0.00 0.09 0.00 0.00 0.00 0.16 0.07
-4.0: 0.55 0.00 0.02 0.00 0.06 0.00 0.23 0.00 0.00 0.00 0.26 0.29
-3.8: 0.57 0.00 0.02 0.00 0.06 0.00 0.23 0.00 0.00 0.00 0.27 0.30
-3.6: 0.68 0.00 0.01 0.00 0.11 0.00 0.26 0.00 0.00 0.01 0.34 0.34
-3.4: 0.97 0.00 0.01 0.00 0.17 0.00 0.37 0.00 0.00 0.02 0.44 0.53
-3.2: 0.91 0.00 0.01 0.00 0.22 0.00 0.33 0.00 0.00 0.02 0.47 0.44
-3.0: 0.87 0.00 0.01 0.00 0.20 0.00 0.32 0.00 0.00 0.02 0.41 0.46
-2.8: 1.07 0.00 0.01 0.00 0.30 0.00 0.38 0.00 0.00 0.03 0.54 0.53
-2.6: 1.23 0.00 0.00 0.00 0.43 0.00 0.40 0.00 0.00 0.02 0.64 0.59
-2.4: 1.44 0.00 0.00 0.00 0.51 0.00 0.49 0.00 0.00 0.01 0.85 0.59
-2.2: 1.62 0.00 0.01 0.01 0.44 0.00 0.64 0.00 0.00 0.01 0.83 0.79
-2.0: 1.72 0.00 0.00 0.00 0.37 0.00 0.77 0.00 0.00 0.01 0.78 0.94
-1.8: 1.96 0.00 0.01 0.00 0.31 0.00 0.98 0.00 0.01 0.01 0.88 1.07
-1.6: 1.58 0.00 0.00 0.00 0.17 0.00 0.86 0.00 0.01 0.01 0.75 0.83
-1.4: 1.08 0.00 0.00 0.00 0.11 0.00 0.60 0.00 0.01 0.00 0.50 0.57
-1.2: 1.29 0.00 0.00 0.00 0.13 0.00 0.73 0.00 0.01 0.00 0.69 0.60
-1.0: 1.24 0.00 0.00 0.00 0.13 0.00 0.69 0.00 0.03 0.01 0.65 0.59
-0.8: 0.95 0.00 0.00 0.00 0.16 0.00 0.49 0.00 0.04 0.00 0.38 0.57
-0.6: 0.74 0.00 0.00 0.00 0.11 0.00 0.40 0.00 0.04 0.00 0.40 0.35
-0.4: 0.25 0.00 0.00 0.00 0.05 0.00 0.13 0.00 0.01 0.00 0.19 0.06
-0.2: 0.06 0.00 0.00 0.00 0.02 0.00 0.03 0.00 0.00 0.00 0.06 0.00
0.0: 0.04 0.00 0.00 0.00 0.01 0.00 0.02 0.00 0.00 0.00 0.04 0.00
0.4: 0.08 0.00 0.00 0.00 0.04 0.00 0.03 0.00 0.00 0.00 0.00 0.08
0.6: 0.19 0.00 0.00 0.00 0.09 0.00 0.06 0.00 0.00 0.00 0.00 0.19
0.8: 0.14 0.00 0.00 0.00 0.07 0.00 0.05 0.00 0.00 0.00 0.00 0.14
1.0: 0.07 0.00 0.00 0.00 0.03 0.00 0.03 0.00 0.00 0.00 0.00 0.07
1.2: 0.02 0.00 0.00 0.00 0.01 0.00 0.01 0.00 0.00 0.00 0.00 0.02
2.6: 0.05 0.00 0.00 0.00 0.00 0.00 0.00 0.00 0.00 0.01 0.02 0.02
2.8: 0.13 0.00 0.00 0.00 0.00 0.00 0.01 0.00 0.00 0.04 0.06 0.06
3.0: 0.16 0.00 0.01 0.00 0.00 0.01 0.02 0.00 0.00 0.04 0.08 0.08
3.2: 0.25 0.00 0.03 0.00 0.00 0.01 0.03 0.01 0.00 0.04 0.13 0.13
3.4: 0.45 0.00 0.11 0.00 0.00 0.00 0.07 0.02 0.00 0.03 0.22 0.22
3.6: 0.52 0.00 0.11 0.00 0.00 0.01 0.08 0.02 0.00 0.04 0.26 0.26
3.8: 0.22 0.00 0.02 0.00 0.00 0.00 0.03 0.01 0.00 0.05 0.11 0.11
4.0: 0.53 0.00 0.02 0.00 0.00 0.01 0.09 0.01 0.00 0.15 0.26 0.26
4.2: 0.41 0.00 0.01 0.00 0.00 0.01 0.06 0.01 0.00 0.13 0.21 0.20
4.4: 0.28 0.00 0.00 0.01 0.00 0.01 0.04 0.01 0.00 0.08 0.14 0.14
4.6: 0.34 0.00 0.00 0.01 0.00 0.00 0.05 0.01 0.00 0.11 0.18 0.16
4.8: 0.43 0.01 0.00 0.04 0.00 0.01 0.07 0.02 0.00 0.10 0.24 0.19
5.0: 0.48 0.01 0.00 0.04 0.00 0.02 0.08 0.02 0.00 0.09 0.22 0.26
5.2: 0.50 0.04 0.00 0.03 0.00 0.02 0.09 0.03 0.00 0.07 0.26 0.24
5.4: 0.50 0.05 0.00 0.05 0.00 0.02 0.10 0.04 0.00 0.02 0.26 0.24
5.6: 0.44 0.05 0.00 0.04 0.00 0.02 0.09 0.03 0.00 0.00 0.21 0.23
5.8: 0.32 0.03 0.00 0.04 0.00 0.01 0.06 0.02 0.00 0.00 0.16 0.15
6.0: 0.23 0.01 0.00 0.03 0.00 0.01 0.03 0.02 0.00 0.00 0.09 0.14
6.2: 0.17 0.00 0.00 0.01 0.00 0.01 0.01 0.01 0.00 0.00 0.08 0.09
6.4: 0.21 0.00 0.01 0.00 0.00 0.01 0.02 0.02 0.00 0.00 0.11 0.10
6.6: 0.48 0.00 0.04 0.00 0.00 0.02 0.04 0.05 0.00 0.00 0.25 0.23
6.8: 0.73 0.01 0.08 0.00 0.00 0.03 0.06 0.08 0.00 0.01 0.36 0.37
7.0: 0.51 0.00 0.05 0.00 0.00 0.02 0.04 0.05 0.00 0.01 0.26 0.26
7.2: 0.47 0.00 0.04 0.00 0.00 0.01 0.04 0.05 0.00 0.01 0.23 0.24
7.4: 0.53 0.00 0.07 0.00 0.00 0.01 0.05 0.06 0.00 0.01 0.27 0.26
7.6: 0.62 0.00 0.06 0.00 0.00 0.02 0.06 0.07 0.00 0.01 0.31 0.31

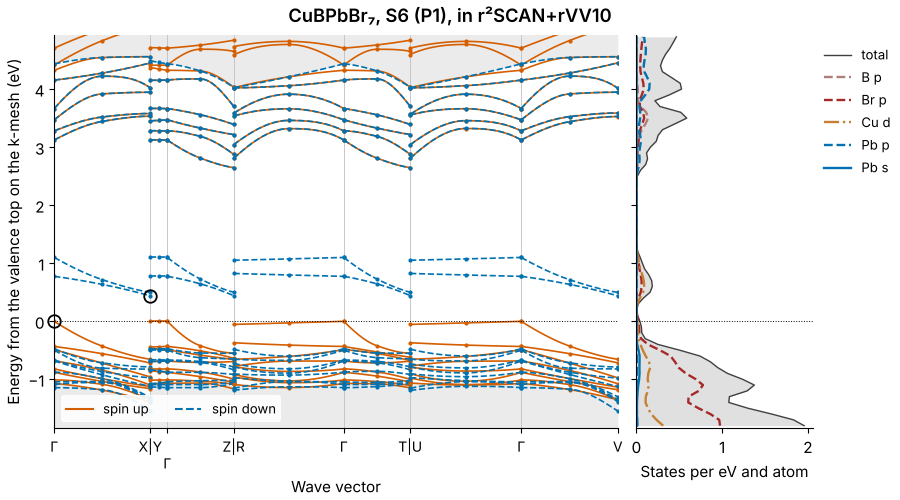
Bands and density of states of S6, in its cell of 20 atoms. The gap is 0.44 eV and indirect. The valence top lies at Γ with most weight on Br p, and the conduction bottom at X with most on Cu d. Dots are calculated levels and lines join them in order of energy; only 16 bands round the valence top were kept for each spin, and any others lie in the grey areas. Rings mark the band edges.

S7, an ordered state, has 20 atoms in the cell that was calculated.
Relaxed:
P-1; a 4.202, b 6.122, c 23.732, α 89.7, β 88.5, γ 83.6
Cu 1d 0.500 0.000 0.000
Cu 1c 0.000 0.500 0.000
B 2i 0.123 0.022 0.238
Pb 2i 0.221 0.739 0.435
Br 2i 0.773 0.861 0.692
Br 2i 0.729 0.271 0.783
Br 2i 0.132 0.794 0.812
Br 2i 0.255 0.366 0.643
Br 2i 0.595 0.685 0.939
Br 2i 0.298 0.263 0.463
Br 2i 0.896 0.812 0.062
Cu has 4 Br at 2.41–2.44 Å; B has 3 Br at 1.89–1.91 Å; Pb has 6 Br at 2.85–3.34 Å.
By those neighbours, the Cu polyhedra share edges with one another and form chains; no two B share an anion; the Pb polyhedra share corners and edges with one another and form sheets. All the bonds between cations and anions together form isolated groups, chains and sheets.
Volume 30.33 Å³/atom. Energy +1.9 meV/atom above DFT's lowest, where the learned potential had +2.1 above its own lowest of these.
On the final k-mesh, 6×4×1, the largest force is 0.034 eV/Å.
The gap is 0.43 eV, and the smallest direct one 1.00 eV.
The valence top lies at k = (0.000, 0.000, 0.000) in the calculated cell's axes in the up spin, and is 69% Br p and 31% Cu d. Its inverse masses along x, y and z are 0.82, 2.29 and 0.00 per electron mass.
The conduction bottom lies at Y in the down spin, and is 61% Cu d and 36% Br p. Its inverse masses along x, y and z are 0.24, 0.94 and 0.00 per electron mass.
The net moment's size is 2.00 μB for the 20 atoms, with Cu 0.46 and Br 0.00 to 0.20 in the atoms' spheres.
The relaxation and the bands in r²SCAN+rVV10 took 2483 s on 16 CPU cores (AMD EPYC).

S8, an ordered state, has 20 atoms in the cell that was calculated.
Its relaxation, from the learned potential's structure, with the volume in Å³/atom, the pressure in GPa, the largest force in eV/Å and the energy in meV/atom above the last step's:
30.096 +0.56 0.197 +1.28
30.701 +0.35 0.200 +1.24
30.310 +0.03 0.021 +0.09
30.256 +0.04 0.020 +0.02
30.378 -0.01 0.012 0.00
Relaxed:
P1; a 4.211, b 6.129, c 23.800, α 85.9, β 85.8, γ 83.6
Cu 0.325 0.033 0.000
Cu 0.818 0.533 0.999
B 0.086 0.214 0.238
B 0.067 0.117 0.762
Pb 0.890 0.447 0.434
Pb 0.263 0.886 0.566
Br 0.206 0.252 0.691
Br 0.204 0.820 0.783
Br 0.787 0.289 0.812
Br 0.748 0.758 0.643
Br 0.258 0.366 0.939
Br 0.950 0.510 0.217
Br 0.946 0.082 0.309
Br 0.365 0.040 0.188
Br 0.405 0.576 0.357
Br 0.797 0.914 0.463
Br 0.392 0.704 0.062
Br 0.887 0.203 0.060
Br 0.748 0.861 0.938
Br 0.355 0.419 0.537
Cu has 4 Br at 2.40–2.44 Å; B has 3 Br at 1.89–1.91 Å; Pb has 6 Br at 2.85–3.35 Å.
By those neighbours, the Cu polyhedra share edges with one another and form chains; no two B share an anion; the Pb polyhedra share corners and edges with one another and form sheets. All the bonds between cations and anions together form isolated groups, chains and sheets.

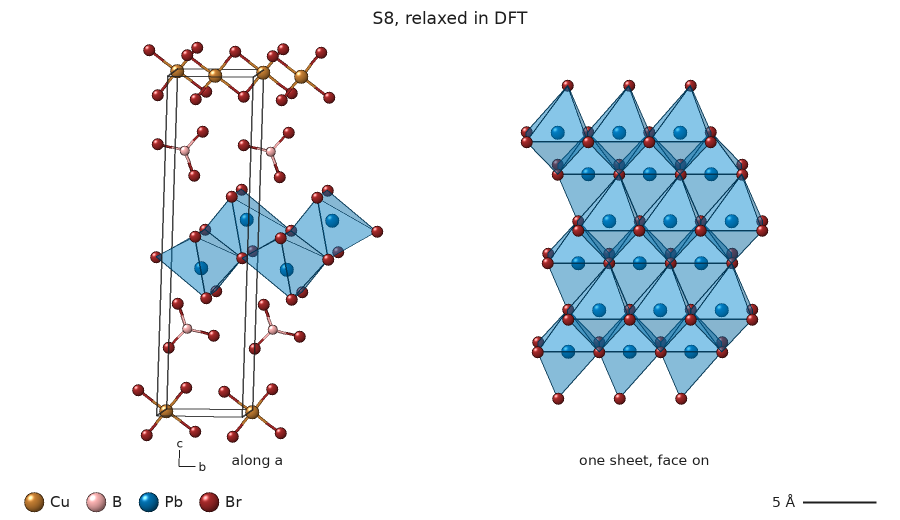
S8, relaxed in DFT, seen along a (left) and as one sheet, face on (right), with its conventional cell outlined. Polyhedra are drawn round Pb.

Volume 30.38 Å³/atom. Energy +1.7 meV/atom above DFT's lowest, where the learned potential had +2.2 above its own lowest of these.
On the final k-mesh, 6×4×1, the largest force is 0.031 eV/Å.
The gap is 0.43 eV, and the smallest direct one 0.99 eV.
The valence top lies at Γ in the up spin, and is 69% Br p and 31% Cu d. Its inverse masses along x, y and z are 0.81, 2.29 and 0.00 per electron mass.
The conduction bottom lies at Z in the down spin, and is 61% Cu d and 37% Br p. Its inverse masses along x, y and z are 0.29, 0.82 and 0.00 per electron mass.
The net moment's size is 2.00 μB for the 20 atoms, with Cu 0.46 and Br 0.00 to 0.20 in the atoms' spheres.
The relaxation and the bands in r²SCAN+rVV10 took 3321 s on 16 CPU cores (AMD EPYC).
The bands nearest the valence top, in eV from it, for the up spin:
Γ: -1.06 -1.01 -0.88 -0.82 -0.68 -0.50 -0.38 0.00 3.15 3.31 3.48 3.66 4.16 4.32 4.35 4.71
X: -1.07 -1.01 -0.85 -0.82 -0.69 -0.48 -0.39 0.00 3.15 3.31 3.46 3.67 4.16 4.35 4.37 4.72
Y: -1.16 -1.07 -1.05 -1.00 -0.72 -0.66 -0.61 -0.54 2.66 2.89 3.24 3.41 3.71 4.03 4.66 4.84
Z: -1.36 -1.32 -1.16 -1.12 -1.10 -0.96 -0.75 -0.67 3.55 3.60 3.97 4.03 4.46 4.58 5.11 5.26
R: -1.07 -0.95 -0.90 -0.80 -0.76 -0.64 -0.34 -0.05 2.81 3.05 3.55 3.60 4.04 4.05 4.54 4.74
T: -1.05 -0.96 -0.89 -0.80 -0.77 -0.64 -0.34 -0.05 2.81 3.05 3.57 3.58 4.04 4.05 4.53 4.74
U: -1.34 -1.31 -1.18 -1.12 -1.10 -0.96 -0.75 -0.67 3.55 3.60 3.96 4.03 4.46 4.58 5.11 5.26
V: -1.12 -1.08 -1.05 -1.00 -0.72 -0.65 -0.62 -0.54 2.66 2.89 3.24 3.41 3.71 4.03 4.66 4.84
0.5 of the way from Γ to X: -1.07 -1.01 -0.86 -0.82 -0.69 -0.49 -0.38 0.00 3.15 3.31 3.47 3.66 4.16 4.34 4.36 4.72
0.5 of the way from Y to Γ: -1.06 -1.02 -0.95 -0.87 -0.70 -0.58 -0.48 -0.43 2.82 3.21 3.35 3.57 4.18 4.32 4.68 4.73
0.5 of the way from Γ to Z: -1.17 -1.09 -1.03 -0.97 -0.83 -0.71 -0.55 -0.44 3.46 3.54 3.93 4.23 4.29 4.56 4.83 5.03
0.5 of the way from R to Γ: -1.13 -1.06 -1.02 -0.86 -0.68 -0.60 -0.37 -0.03 3.33 3.48 3.67 3.92 4.07 4.22 4.77 4.81
0.5 of the way from Γ to T: -1.10 -1.07 -1.02 -0.86 -0.68 -0.60 -0.37 -0.03 3.33 3.47 3.67 3.92 4.07 4.22 4.77 4.81
0.5 of the way from U to Γ: -1.16 -1.09 -1.03 -0.97 -0.83 -0.71 -0.55 -0.44 3.46 3.54 3.93 4.23 4.29 4.56 4.83 5.04
0.5 of the way from Γ to V: -1.07 -1.03 -0.94 -0.87 -0.71 -0.56 -0.49 -0.43 2.82 3.21 3.35 3.56 4.18 4.32 4.69 4.72
The bands nearest the valence top, in eV from it, for the down spin:
Γ: -1.12 -1.10 -1.04 -0.87 -0.67 -0.67 -0.50 -0.47 0.79 1.10 3.15 3.32 3.48 3.66 4.16 4.43
X: -1.12 -1.10 -1.06 -0.84 -0.68 -0.66 -0.50 -0.47 0.79 1.10 3.15 3.32 3.47 3.67 4.16 4.48
Y: -1.05 -1.03 -1.02 -0.92 -0.86 -0.77 -0.63 -0.55 0.44 0.49 2.66 2.89 3.24 3.41 3.71 4.03
Z: -1.53 -1.36 -1.32 -1.28 -1.11 -0.96 -0.84 -0.80 0.43 0.49 3.55 3.61 3.97 4.03 4.46 4.58
R: -1.16 -1.13 -0.96 -0.89 -0.77 -0.71 -0.64 -0.49 0.84 1.05 2.81 3.05 3.56 3.60 4.04 4.05
T: -1.18 -1.14 -0.95 -0.88 -0.77 -0.72 -0.63 -0.49 0.84 1.05 2.81 3.05 3.57 3.58 4.04 4.05
U: -1.54 -1.36 -1.33 -1.27 -1.11 -0.97 -0.83 -0.79 0.43 0.49 3.55 3.60 3.96 4.03 4.46 4.58
V: -1.05 -1.03 -1.02 -0.92 -0.86 -0.77 -0.63 -0.55 0.44 0.49 2.66 2.89 3.24 3.41 3.71 4.03
0.5 of the way from Γ to X: -1.12 -1.10 -1.06 -0.85 -0.68 -0.66 -0.50 -0.47 0.79 1.10 3.15 3.32 3.48 3.66 4.16 4.46
0.5 of the way from Y to Γ: -1.14 -1.08 -1.02 -0.87 -0.71 -0.69 -0.62 -0.54 0.66 0.72 2.82 3.21 3.35 3.57 4.18 4.32
0.5 of the way from Γ to Z: -1.17 -1.05 -1.03 -0.98 -0.93 -0.85 -0.81 -0.70 0.64 0.71 3.46 3.54 3.93 4.23 4.29 4.56
0.5 of the way from R to Γ: -1.10 -1.04 -1.02 -0.93 -0.89 -0.81 -0.67 -0.59 0.81 1.08 3.33 3.48 3.67 3.92 4.07 4.22
0.5 of the way from Γ to T: -1.12 -1.04 -1.02 -0.94 -0.88 -0.82 -0.67 -0.59 0.81 1.08 3.34 3.48 3.67 3.92 4.07 4.22
0.5 of the way from U to Γ: -1.16 -1.05 -1.03 -0.98 -0.92 -0.87 -0.80 -0.70 0.64 0.71 3.46 3.55 3.93 4.24 4.29 4.56
0.5 of the way from Γ to V: -1.13 -1.08 -1.04 -0.85 -0.71 -0.69 -0.63 -0.54 0.66 0.72 2.82 3.21 3.35 3.57 4.18 4.32
The density of states per eV and atom, smeared by 0.1 eV, against the energy in eV from the valence top. An orbital's share counts only what lies in the atoms' spheres. Energies with no states are left out. Columns: total, B s, B p, Cu s, Cu d, Br s, Br p, Br d, Pb s, Pb p, up, down.
-8.0: 0.02 0.00 0.00 0.00 0.00 0.00 0.00 0.00 0.01 0.00 0.01 0.01
-7.8: 0.22 0.00 0.00 0.00 0.00 0.00 0.02 0.00 0.12 0.00 0.11 0.11
-7.6: 0.41 0.00 0.00 0.00 0.00 0.01 0.03 0.00 0.24 0.00 0.21 0.21
-7.4: 0.22 0.00 0.00 0.00 0.00 0.01 0.02 0.00 0.12 0.00 0.11 0.11
-7.2: 0.44 0.08 0.00 0.00 0.00 0.05 0.12 0.00 0.06 0.00 0.22 0.22
-7.0: 0.62 0.13 0.00 0.00 0.00 0.07 0.19 0.01 0.03 0.00 0.31 0.31
-6.8: 0.05 0.01 0.00 0.00 0.00 0.01 0.02 0.00 0.00 0.00 0.03 0.03
-5.6: 0.01 0.00 0.00 0.00 0.00 0.00 0.00 0.00 0.00 0.00 0.01 0.00
-5.4: 0.07 0.00 0.00 0.01 0.01 0.00 0.03 0.00 0.00 0.00 0.06 0.02
-5.2: 0.15 0.00 0.00 0.02 0.01 0.00 0.06 0.00 0.00 0.00 0.08 0.07
-5.0: 0.39 0.00 0.02 0.02 0.04 0.01 0.16 0.00 0.00 0.00 0.25 0.14
-4.8: 1.24 0.00 0.13 0.02 0.12 0.02 0.53 0.01 0.00 0.00 0.66 0.58
-4.6: 1.23 0.00 0.12 0.02 0.17 0.03 0.50 0.01 0.00 0.00 0.72 0.51
-4.4: 0.37 0.00 0.02 0.01 0.06 0.01 0.14 0.00 0.00 0.00 0.20 0.17
-4.2: 0.21 0.00 0.01 0.00 0.04 0.00 0.08 0.00 0.00 0.00 0.14 0.06
-4.0: 0.52 0.00 0.01 0.00 0.05 0.00 0.21 0.00 0.00 0.00 0.25 0.28
-3.8: 0.59 0.00 0.02 0.00 0.06 0.00 0.24 0.00 0.00 0.00 0.28 0.32
-3.6: 0.66 0.00 0.01 0.00 0.11 0.00 0.26 0.00 0.00 0.01 0.33 0.33
-3.4: 0.95 0.00 0.01 0.00 0.17 0.00 0.36 0.00 0.00 0.02 0.43 0.52
-3.2: 0.93 0.00 0.02 0.00 0.22 0.00 0.33 0.00 0.00 0.02 0.48 0.45
-3.0: 0.87 0.00 0.01 0.00 0.20 0.00 0.31 0.00 0.00 0.02 0.41 0.45
-2.8: 1.05 0.00 0.01 0.00 0.30 0.00 0.37 0.00 0.00 0.03 0.53 0.52
-2.6: 1.22 0.00 0.00 0.00 0.43 0.00 0.40 0.00 0.00 0.02 0.63 0.58
-2.4: 1.42 0.00 0.00 0.00 0.51 0.00 0.48 0.00 0.00 0.01 0.83 0.59
-2.2: 1.57 0.00 0.01 0.01 0.45 0.00 0.61 0.00 0.00 0.01 0.82 0.75
-2.0: 1.73 0.00 0.01 0.00 0.37 0.00 0.77 0.00 0.00 0.01 0.78 0.95
-1.8: 2.00 0.00 0.01 0.00 0.31 0.00 1.00 0.00 0.01 0.01 0.91 1.09
-1.6: 1.64 0.00 0.00 0.00 0.17 0.00 0.90 0.00 0.01 0.01 0.77 0.87
-1.4: 1.08 0.00 0.00 0.00 0.11 0.00 0.60 0.00 0.01 0.00 0.51 0.57
-1.2: 1.26 0.00 0.00 0.00 0.13 0.00 0.71 0.00 0.01 0.00 0.68 0.58
-1.0: 1.28 0.00 0.00 0.00 0.13 0.00 0.72 0.00 0.03 0.01 0.67 0.61
-0.8: 0.97 0.00 0.00 0.00 0.16 0.00 0.50 0.00 0.04 0.00 0.39 0.58
-0.6: 0.73 0.00 0.00 0.00 0.10 0.00 0.39 0.00 0.04 0.00 0.38 0.35
-0.4: 0.27 0.00 0.00 0.00 0.05 0.00 0.14 0.00 0.01 0.00 0.20 0.07
-0.2: 0.07 0.00 0.00 0.00 0.02 0.00 0.04 0.00 0.00 0.00 0.07 0.00
0.0: 0.04 0.00 0.00 0.00 0.01 0.00 0.02 0.00 0.00 0.00 0.04 0.00
0.4: 0.09 0.00 0.00 0.00 0.04 0.00 0.03 0.00 0.00 0.00 0.00 0.09
0.6: 0.18 0.00 0.00 0.00 0.09 0.00 0.06 0.00 0.00 0.00 0.00 0.18
0.8: 0.15 0.00 0.00 0.00 0.07 0.00 0.05 0.00 0.00 0.00 0.00 0.15
1.0: 0.07 0.00 0.00 0.00 0.03 0.00 0.03 0.00 0.00 0.00 0.00 0.07
1.2: 0.02 0.00 0.00 0.00 0.01 0.00 0.01 0.00 0.00 0.00 0.00 0.02
2.6: 0.04 0.00 0.00 0.00 0.00 0.00 0.00 0.00 0.00 0.01 0.02 0.02
2.8: 0.13 0.00 0.00 0.00 0.00 0.00 0.01 0.00 0.00 0.04 0.07 0.07
3.0: 0.15 0.00 0.01 0.00 0.00 0.01 0.02 0.00 0.00 0.04 0.08 0.08
3.2: 0.24 0.00 0.03 0.00 0.00 0.01 0.03 0.01 0.00 0.05 0.12 0.12
3.4: 0.42 0.00 0.10 0.00 0.00 0.00 0.06 0.02 0.00 0.03 0.21 0.21
3.6: 0.56 0.00 0.13 0.00 0.00 0.01 0.09 0.03 0.00 0.04 0.28 0.28
3.8: 0.21 0.00 0.02 0.00 0.00 0.00 0.03 0.01 0.00 0.05 0.10 0.10
4.0: 0.52 0.00 0.02 0.00 0.00 0.01 0.08 0.01 0.00 0.15 0.26 0.26
4.2: 0.43 0.00 0.01 0.00 0.00 0.01 0.07 0.01 0.00 0.13 0.22 0.21
4.4: 0.29 0.00 0.00 0.01 0.00 0.01 0.04 0.01 0.00 0.08 0.14 0.14
4.6: 0.35 0.00 0.00 0.01 0.00 0.01 0.05 0.01 0.00 0.11 0.18 0.17
4.8: 0.43 0.00 0.00 0.04 0.00 0.01 0.07 0.02 0.00 0.10 0.23 0.20
5.0: 0.45 0.01 0.00 0.03 0.00 0.01 0.08 0.02 0.00 0.09 0.21 0.24
5.2: 0.47 0.03 0.00 0.03 0.00 0.02 0.09 0.03 0.00 0.07 0.25 0.22
5.4: 0.51 0.05 0.00 0.05 0.00 0.02 0.10 0.04 0.00 0.02 0.26 0.24
5.6: 0.48 0.06 0.00 0.04 0.00 0.02 0.10 0.04 0.00 0.00 0.23 0.25
5.8: 0.33 0.03 0.00 0.04 0.00 0.01 0.07 0.02 0.00 0.00 0.17 0.16
6.0: 0.22 0.00 0.00 0.03 0.00 0.01 0.03 0.01 0.00 0.00 0.09 0.13
6.2: 0.18 0.00 0.00 0.01 0.00 0.01 0.02 0.01 0.00 0.00 0.08 0.09
6.4: 0.20 0.00 0.01 0.00 0.00 0.01 0.01 0.02 0.00 0.00 0.10 0.10
6.6: 0.51 0.00 0.05 0.00 0.00 0.02 0.04 0.05 0.00 0.00 0.27 0.25
6.8: 0.68 0.01 0.07 0.00 0.00 0.03 0.06 0.07 0.00 0.01 0.34 0.35
7.0: 0.49 0.00 0.05 0.00 0.00 0.02 0.04 0.05 0.00 0.01 0.25 0.25
7.2: 0.46 0.00 0.04 0.00 0.00 0.01 0.04 0.05 0.00 0.01 0.23 0.23
7.4: 0.56 0.00 0.07 0.00 0.00 0.02 0.06 0.07 0.00 0.01 0.28 0.28
7.6: 0.63 0.00 0.07 0.00 0.00 0.02 0.06 0.07 0.00 0.01 0.31 0.31

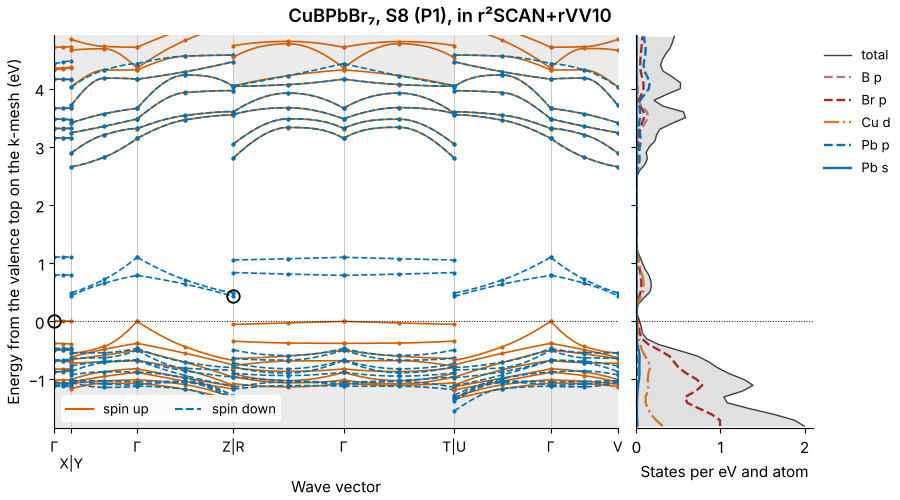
Bands and density of states of S8, in its cell of 20 atoms. The gap is 0.43 eV and indirect. The valence top lies at Γ with most weight on Br p, and the conduction bottom at Z with most on Cu d. Dots are calculated levels and lines join them in order of energy; only 16 bands round the valence top were kept for each spin, and any others lie in the grey areas. Rings mark the band edges.

S9, an ordered state, has 20 atoms in the cell that was calculated.
Its relaxation, from the learned potential's structure, with the volume in Å³/atom, the pressure in GPa, the largest force in eV/Å and the energy in meV/atom above the last step's:
30.116 +0.57 0.198 +1.23
30.721 +0.34 0.200 +1.16
30.367 +0.03 0.026 +0.05
30.320 +0.02 0.015 0.00
Relaxed:
P1; a 4.202, b 6.121, c 23.797, α 89.8, β 85.5, γ 83.7
Cu 0.236 0.634 0.001
Cu 0.736 0.133 0.000
B 0.770 0.724 0.238
B 0.701 0.771 0.762
Pb 0.556 0.008 0.435
Pb 0.918 0.486 0.566
Br 0.845 0.888 0.692
Br 0.838 0.479 0.783
Br 0.415 0.955 0.813
Br 0.396 0.383 0.643
Br 0.852 0.816 0.940
Br 0.635 0.017 0.218
Br 0.624 0.607 0.309
Br 0.056 0.540 0.188
Br 0.078 0.113 0.358
Br 0.461 0.483 0.463
Br 0.118 0.950 0.062
Br 0.618 0.448 0.062
Br 0.356 0.320 0.938
Br 0.013 0.011 0.538
Cu has 4 Br at 2.40–2.45 Å; B has 3 Br at 1.89–1.91 Å; Pb has 6 Br at 2.85–3.34 Å.
By those neighbours, the Cu polyhedra share edges with one another and form chains; no two B share an anion; the Pb polyhedra share corners and edges with one another and form sheets. All the bonds between cations and anions together form isolated groups, chains and sheets.

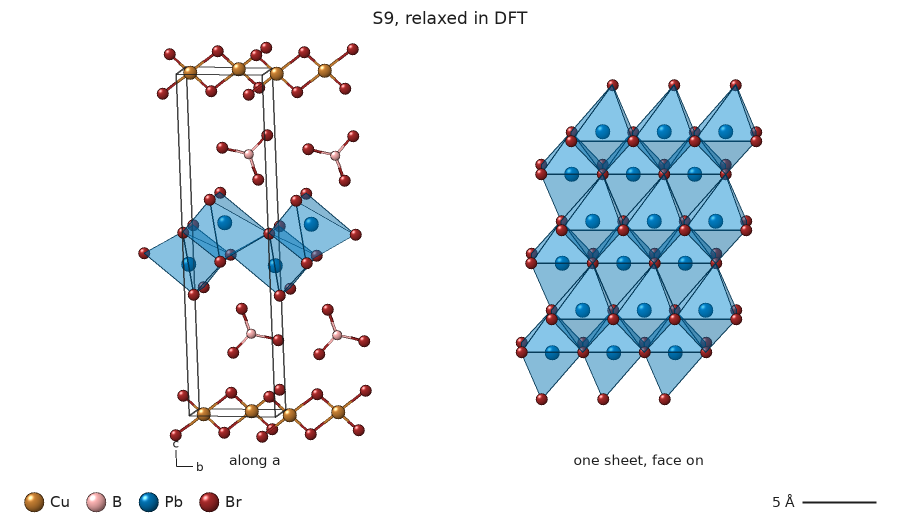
S9, relaxed in DFT, seen along a (left) and as one sheet, face on (right), with its conventional cell outlined. Polyhedra are drawn round Pb.

Volume 30.32 Å³/atom. Energy +1.8 meV/atom above DFT's lowest, where the learned potential had +2.2 above its own lowest of these.
On the final k-mesh, 6×4×1, the largest force is 0.035 eV/Å.
The gap is 0.42 eV, and the smallest direct one 1.01 eV.
The valence top lies at k = (0.000, 0.000, 0.000) in the calculated cell's axes in the up spin, and is 69% Br p and 31% Cu d. Its inverse masses along x, y and z are 0.83, 2.31 and 0.00 per electron mass.
The conduction bottom lies at Z in the down spin, and is 62% Cu d and 36% Br p. Its inverse masses along x, y and z are 0.29, 0.67 and 0.00 per electron mass.
The net moment's size is 2.00 μB for the 20 atoms, with Cu 0.46 and Br 0.00 to 0.20 in the atoms' spheres.
The relaxation and the bands in r²SCAN+rVV10 took 2918 s on 16 CPU cores (AMD EPYC).
The bands nearest the valence top, in eV from it, for the up spin:
Γ: -1.08 -1.03 -0.91 -0.81 -0.71 -0.50 -0.41 0.00 3.12 3.28 3.46 3.65 4.18 4.30 4.38 4.70
X: -1.09 -1.02 -0.87 -0.81 -0.70 -0.52 -0.40 0.00 3.12 3.29 3.44 3.65 4.17 4.35 4.39 4.71
Y: -1.16 -1.08 -1.02 -0.98 -0.71 -0.68 -0.64 -0.56 2.62 2.85 3.22 3.38 3.68 4.00 4.63 4.82
Z: -1.37 -1.34 -1.21 -1.14 -1.10 -0.98 -0.76 -0.69 3.53 3.60 3.93 3.99 4.45 4.55 5.07 5.26
R_2: -1.05 -0.97 -0.91 -0.83 -0.75 -0.66 -0.34 -0.06 2.76 3.01 3.54 3.60 4.00 4.00 4.54 4.70
T_2: -1.07 -0.97 -0.91 -0.81 -0.77 -0.66 -0.34 -0.06 2.76 3.01 3.56 3.58 4.00 4.00 4.55 4.69
U_2: -1.35 -1.30 -1.23 -1.13 -1.08 -0.99 -0.77 -0.69 3.54 3.59 3.93 3.99 4.45 4.56 5.07 5.26
V_2: -1.13 -1.09 -1.02 -0.98 -0.71 -0.67 -0.66 -0.56 2.62 2.85 3.22 3.38 3.67 4.00 4.63 4.82
0.5 of the way from Γ to X: -1.09 -1.02 -0.89 -0.81 -0.70 -0.51 -0.40 0.00 3.12 3.29 3.45 3.65 4.17 4.33 4.38 4.71
0.5 of the way from Y to Γ: -1.08 -1.03 -0.95 -0.88 -0.72 -0.57 -0.51 -0.44 2.81 3.18 3.33 3.53 4.17 4.30 4.68 4.72
0.5 of the way from Γ to Z: -1.16 -1.14 -1.05 -0.98 -0.85 -0.73 -0.56 -0.45 3.45 3.52 3.91 4.20 4.29 4.53 4.83 5.03
0.5 of the way from R_2 to Γ: -1.14 -1.08 -1.04 -0.88 -0.70 -0.62 -0.38 -0.03 3.32 3.47 3.65 3.89 4.04 4.20 4.76 4.82
0.5 of the way from Γ to T_2: -1.12 -1.07 -1.05 -0.89 -0.70 -0.62 -0.38 -0.03 3.32 3.46 3.65 3.89 4.04 4.20 4.76 4.82
0.5 of the way from U_2 to Γ: -1.16 -1.13 -1.04 -0.99 -0.85 -0.73 -0.56 -0.45 3.44 3.53 3.91 4.20 4.28 4.53 4.83 5.03
0.5 of the way from Γ to V_2: -1.07 -1.03 -0.97 -0.87 -0.73 -0.57 -0.51 -0.44 2.81 3.18 3.33 3.54 4.17 4.29 4.67 4.73
The bands nearest the valence top, in eV from it, for the down spin:
Γ: -1.12 -1.11 -1.07 -0.90 -0.73 -0.65 -0.50 -0.49 0.79 1.10 3.12 3.29 3.46 3.65 4.18 4.41
X: -1.14 -1.11 -1.08 -0.86 -0.70 -0.68 -0.50 -0.49 0.79 1.10 3.12 3.30 3.44 3.65 4.17 4.46
Y: -1.11 -1.04 -0.97 -0.95 -0.83 -0.79 -0.66 -0.56 0.45 0.47 2.62 2.85 3.22 3.38 3.68 4.00
Z: -1.54 -1.38 -1.33 -1.30 -1.14 -1.00 -0.84 -0.79 0.42 0.47 3.54 3.60 3.93 3.99 4.45 4.55
R_2: -1.19 -1.15 -0.97 -0.91 -0.78 -0.73 -0.66 -0.49 0.84 1.05 2.76 3.01 3.54 3.60 4.00 4.00
T_2: -1.18 -1.15 -0.98 -0.90 -0.80 -0.71 -0.66 -0.49 0.84 1.05 2.76 3.01 3.56 3.58 4.00 4.00
U_2: -1.54 -1.40 -1.34 -1.26 -1.15 -0.99 -0.84 -0.79 0.42 0.47 3.54 3.59 3.94 4.00 4.45 4.56
V_2: -1.12 -1.04 -0.97 -0.95 -0.83 -0.79 -0.66 -0.56 0.45 0.47 2.62 2.85 3.22 3.38 3.68 4.00
0.5 of the way from Γ to X: -1.13 -1.11 -1.08 -0.88 -0.72 -0.66 -0.50 -0.49 0.79 1.10 3.12 3.29 3.45 3.65 4.18 4.43
0.5 of the way from Y to Γ: -1.16 -1.10 -1.01 -0.90 -0.74 -0.69 -0.62 -0.56 0.66 0.71 2.81 3.19 3.33 3.54 4.17 4.30
0.5 of the way from Γ to Z: -1.18 -1.07 -1.05 -1.01 -0.92 -0.88 -0.82 -0.73 0.63 0.70 3.45 3.53 3.91 4.20 4.29 4.53
0.5 of the way from R_2 to Γ: -1.14 -1.06 -1.05 -0.95 -0.89 -0.84 -0.69 -0.61 0.81 1.07 3.32 3.47 3.65 3.89 4.04 4.20
0.5 of the way from Γ to T_2: -1.15 -1.06 -1.05 -0.95 -0.89 -0.84 -0.68 -0.61 0.81 1.07 3.33 3.46 3.66 3.89 4.04 4.20
0.5 of the way from U_2 to Γ: -1.19 -1.07 -1.06 -0.99 -0.92 -0.89 -0.82 -0.72 0.63 0.70 3.45 3.53 3.91 4.20 4.29 4.53
0.5 of the way from Γ to V_2: -1.15 -1.10 -1.00 -0.90 -0.74 -0.69 -0.62 -0.56 0.66 0.71 2.81 3.18 3.33 3.54 4.17 4.30
The density of states per eV and atom, smeared by 0.1 eV, against the energy in eV from the valence top. An orbital's share counts only what lies in the atoms' spheres. Energies with no states are left out. Columns: total, B s, B p, Cu d, Br s, Br p, Br d, Pb s, Pb p, up, down.
-8.0: 0.03 0.00 0.00 0.00 0.00 0.00 0.00 0.02 0.00 0.02 0.02
-7.8: 0.27 0.00 0.00 0.00 0.01 0.02 0.00 0.15 0.00 0.14 0.14
-7.6: 0.39 0.00 0.00 0.00 0.01 0.03 0.00 0.22 0.00 0.20 0.20
-7.4: 0.21 0.00 0.00 0.00 0.01 0.02 0.00 0.11 0.00 0.10 0.10
-7.2: 0.47 0.09 0.00 0.00 0.05 0.13 0.01 0.05 0.00 0.24 0.23
-7.0: 0.58 0.13 0.00 0.00 0.07 0.18 0.01 0.02 0.00 0.29 0.29
-6.8: 0.04 0.01 0.00 0.00 0.00 0.01 0.00 0.00 0.00 0.02 0.02
-5.6: 0.01 0.00 0.00 0.00 0.00 0.01 0.00 0.00 0.00 0.01 0.00
-5.4: 0.08 0.00 0.00 0.01 0.00 0.03 0.00 0.00 0.00 0.06 0.02
-5.2: 0.15 0.00 0.00 0.02 0.00 0.06 0.00 0.00 0.00 0.08 0.07
-5.0: 0.41 0.00 0.03 0.04 0.01 0.17 0.00 0.00 0.00 0.27 0.15
-4.8: 1.28 0.00 0.13 0.12 0.02 0.54 0.01 0.00 0.00 0.68 0.60
-4.6: 1.22 0.00 0.12 0.17 0.03 0.50 0.01 0.00 0.00 0.72 0.51
-4.4: 0.32 0.00 0.02 0.05 0.01 0.12 0.00 0.00 0.00 0.18 0.14
-4.2: 0.22 0.00 0.01 0.04 0.00 0.08 0.00 0.00 0.00 0.15 0.07
-4.0: 0.53 0.00 0.01 0.05 0.00 0.22 0.00 0.00 0.00 0.25 0.29
-3.8: 0.61 0.00 0.02 0.06 0.00 0.25 0.00 0.00 0.00 0.29 0.32
-3.6: 0.69 0.00 0.01 0.11 0.00 0.27 0.00 0.00 0.01 0.33 0.35
-3.4: 0.96 0.00 0.01 0.17 0.00 0.37 0.00 0.00 0.02 0.44 0.52
-3.2: 0.93 0.00 0.01 0.22 0.00 0.33 0.00 0.00 0.02 0.47 0.45
-3.0: 0.87 0.00 0.01 0.20 0.00 0.32 0.00 0.00 0.02 0.41 0.46
-2.8: 1.05 0.00 0.01 0.30 0.00 0.37 0.00 0.00 0.02 0.53 0.52
-2.6: 1.18 0.00 0.00 0.43 0.00 0.38 0.00 0.00 0.02 0.61 0.57
-2.4: 1.45 0.00 0.00 0.51 0.00 0.49 0.00 0.00 0.01 0.86 0.59
-2.2: 1.59 0.00 0.01 0.44 0.00 0.63 0.00 0.00 0.01 0.81 0.78
-2.0: 1.75 0.00 0.01 0.37 0.00 0.79 0.00 0.01 0.01 0.80 0.96
-1.8: 2.01 0.00 0.01 0.31 0.00 1.01 0.00 0.01 0.01 0.92 1.09
-1.6: 1.60 0.00 0.00 0.17 0.00 0.88 0.00 0.01 0.01 0.75 0.86
-1.4: 1.04 0.00 0.00 0.11 0.00 0.58 0.00 0.01 0.00 0.49 0.55
-1.2: 1.28 0.00 0.00 0.13 0.00 0.72 0.00 0.02 0.00 0.69 0.59
-1.0: 1.23 0.00 0.00 0.13 0.00 0.69 0.00 0.03 0.01 0.64 0.59
-0.8: 0.95 0.00 0.00 0.16 0.00 0.50 0.00 0.03 0.00 0.39 0.56
-0.6: 0.71 0.00 0.00 0.10 0.00 0.38 0.00 0.04 0.00 0.37 0.34
-0.4: 0.24 0.00 0.00 0.04 0.00 0.13 0.00 0.01 0.00 0.18 0.06
-0.2: 0.07 0.00 0.00 0.02 0.00 0.04 0.00 0.00 0.00 0.07 0.00
0.0: 0.04 0.00 0.00 0.01 0.00 0.02 0.00 0.00 0.00 0.04 0.00
0.4: 0.09 0.00 0.00 0.05 0.00 0.03 0.00 0.00 0.00 0.00 0.09
0.6: 0.17 0.00 0.00 0.09 0.00 0.06 0.00 0.00 0.00 0.00 0.17
0.8: 0.14 0.00 0.00 0.07 0.00 0.05 0.00 0.00 0.00 0.00 0.14
1.0: 0.07 0.00 0.00 0.03 0.00 0.03 0.00 0.00 0.00 0.00 0.07
1.2: 0.01 0.00 0.00 0.01 0.00 0.01 0.00 0.00 0.00 0.00 0.01
2.6: 0.06 0.00 0.00 0.00 0.00 0.00 0.00 0.00 0.02 0.03 0.03
2.8: 0.12 0.00 0.00 0.00 0.00 0.01 0.00 0.00 0.04 0.06 0.06
3.0: 0.17 0.00 0.01 0.00 0.01 0.02 0.00 0.00 0.05 0.09 0.08
3.2: 0.24 0.00 0.03 0.00 0.01 0.03 0.01 0.00 0.04 0.12 0.12
3.4: 0.44 0.00 0.10 0.00 0.00 0.07 0.02 0.00 0.03 0.22 0.22
3.6: 0.53 0.00 0.12 0.00 0.01 0.08 0.03 0.00 0.04 0.26 0.27
3.8: 0.25 0.00 0.02 0.00 0.01 0.04 0.01 0.00 0.06 0.12 0.13
4.0: 0.53 0.00 0.02 0.00 0.01 0.09 0.01 0.00 0.15 0.26 0.26
4.2: 0.38 0.00 0.00 0.00 0.01 0.06 0.01 0.00 0.12 0.19 0.19
4.4: 0.29 0.00 0.00 0.00 0.01 0.04 0.01 0.00 0.09 0.15 0.14
4.6: 0.36 0.00 0.00 0.00 0.01 0.05 0.01 0.00 0.11 0.19 0.17
4.8: 0.42 0.00 0.00 0.00 0.01 0.06 0.02 0.00 0.10 0.23 0.19
5.0: 0.45 0.01 0.00 0.00 0.01 0.08 0.02 0.00 0.09 0.21 0.24
5.2: 0.48 0.04 0.00 0.00 0.02 0.09 0.03 0.00 0.07 0.25 0.23
5.4: 0.51 0.05 0.00 0.00 0.02 0.10 0.04 0.00 0.02 0.27 0.24
5.6: 0.48 0.06 0.00 0.00 0.02 0.10 0.04 0.00 0.00 0.23 0.25
5.8: 0.31 0.02 0.00 0.00 0.01 0.06 0.02 0.00 0.00 0.16 0.15
6.0: 0.21 0.00 0.00 0.00 0.01 0.03 0.01 0.00 0.00 0.08 0.13
6.2: 0.17 0.00 0.00 0.00 0.01 0.01 0.01 0.00 0.00 0.08 0.09
6.4: 0.22 0.00 0.01 0.00 0.01 0.02 0.02 0.00 0.00 0.11 0.11
6.6: 0.55 0.00 0.05 0.00 0.02 0.04 0.05 0.00 0.00 0.28 0.27
6.8: 0.64 0.01 0.07 0.00 0.03 0.06 0.07 0.00 0.01 0.31 0.32
7.0: 0.52 0.00 0.05 0.00 0.02 0.04 0.05 0.00 0.01 0.26 0.26
7.2: 0.44 0.00 0.04 0.00 0.01 0.04 0.05 0.00 0.01 0.22 0.22
7.4: 0.57 0.00 0.07 0.00 0.02 0.06 0.07 0.00 0.01 0.29 0.28
7.6: 0.65 0.00 0.07 0.00 0.02 0.07 0.07 0.00 0.01 0.33 0.33

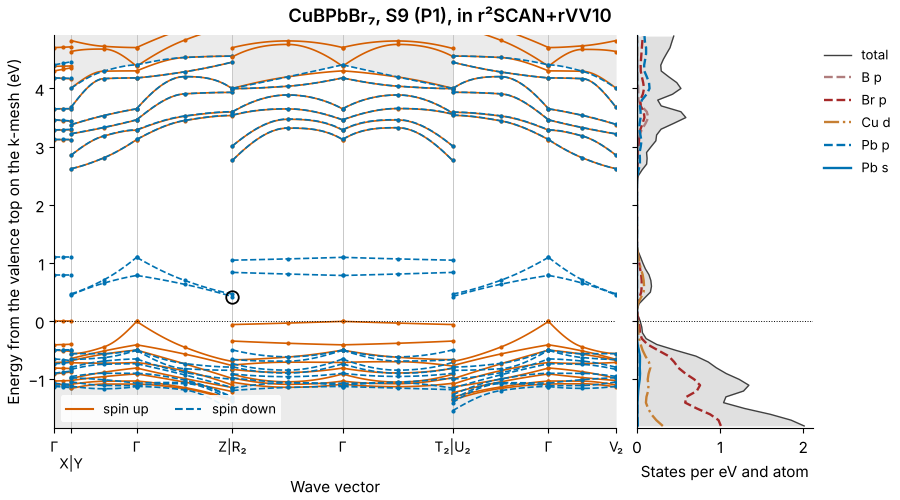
Bands and density of states of S9, in its cell of 20 atoms. The gap is 0.42 eV and indirect. The valence top lies at Γ with most weight on Br p, and the conduction bottom at Z with most on Cu d. Dots are calculated levels and lines join them in order of energy; only 16 bands round the valence top were kept for each spin, and any others lie in the grey areas. A ring marks the conduction bottom.
